# The electronic structure of Yb4Pb3Se3N12, state by state

The nominal charges in Yb4Pb3Se3N12 are Yb +3, Pb +4, Se +4 and N -3. A search with a learned interatomic potential found its low states, of which a few were chosen to stand for the rest. The states were relaxed in DFT (VASP 6.6.1, r²SCAN+rVV10, PAW, a cutoff of 600 eV, no spin-orbit coupling and no U), keeping their symmetry. They were picked by the potential's energies, as the lowest states of the close polymorphs and of some unlike ones, with samples of the orderings, so some low states are left out. The relaxations used a coarser k-mesh than the final energies and bands. Spins started parallel, so other magnetic orders weren't tried here. A structure is given by its space group, its conventional cell in Å and degrees, and one atom of each site, with its Wyckoff position and fractional coordinates. Wave vectors and meshes refer to the primitive cell that was calculated, which isn't always the one printed. An atom's neighbours are those within 1.2 times the distance of its nearest, with each distance scaled by the two atoms' covalent radii, and any within the sum of those radii.

F1-1, one ordering of polymorph F1, has 44 atoms in the cell that was calculated.
Its relaxation, from the learned potential's structure, with the volume in Å³/atom, the pressure in GPa, the largest force in eV/Å and the energy in meV/atom above the last step's:
21.411 +0.50 0.341 +1.69
21.411 +0.48 0.282 +1.50
21.096 +0.75 0.294 +1.50
21.306 +0.35 0.242 -0.22
21.478 +0.32 0.351 +0.70
21.430 +0.12 0.229 -1.22
21.390 +0.36 0.449 +0.32
21.366 +0.33 0.097 -0.99
21.430 +0.13 0.200 -0.74
21.101 +0.42 0.459 -0.73
21.430 +0.17 0.182 -0.09
21.101 +0.41 0.424 -0.03
21.430 +0.16 0.173 -0.33
21.101 +0.40 0.464 -0.34
21.743 -0.04 0.174 0.00
The relaxation didn't finish. Its last structure:
P1; a 6.118, b 6.129, c 25.972, α 83.4, β 88.4, γ 77.1
Yb 0.802 0.078 0.143
Yb 0.811 0.686 0.906
Yb 0.303 0.099 0.098
Yb 0.311 0.713 0.856
Yb 0.305 0.575 0.144
Yb 0.313 0.189 0.903
Yb 0.804 0.601 0.094
Yb 0.813 0.210 0.857
Pb 0.541 0.404 0.000
Pb 0.052 0.516 0.765
Pb 0.564 0.772 0.235
Pb 0.071 0.885 0.000
Pb 0.573 0.999 0.765
Pb 0.042 0.289 0.235
Se 0.526 0.254 0.231
Se 0.577 0.917 0.000
Se 0.089 0.033 0.768
Se 0.079 0.810 0.231
Se 0.035 0.372 0.000
Se 0.536 0.478 0.768
N 0.897 0.883 0.546
N 0.885 0.992 0.361
N 0.056 0.467 0.857
N 0.551 0.353 0.095
N 0.727 0.853 0.545
N 0.837 0.403 0.638
N 0.288 0.744 0.639
N 0.824 0.503 0.452
N 0.064 0.935 0.905
N 0.559 0.820 0.144
N 0.725 0.940 0.359
N 0.790 0.334 0.454
N 0.396 0.385 0.547
N 0.388 0.491 0.361
N 0.568 0.958 0.857
N 0.057 0.846 0.097
N 0.228 0.351 0.545
N 0.342 0.903 0.639
N 0.793 0.239 0.639
N 0.323 0.002 0.452
N 0.559 0.442 0.903
N 0.047 0.329 0.144
N 0.224 0.446 0.360
N 0.293 0.832 0.454
Yb has 4 N at 2.25–2.41 Å; Pb has 1 or 2 N at 2.35–2.51 Å; N–N contacts of 1.10 Å.
By those neighbours, the Yb polyhedra share corners and edges with one another and form sheets; no two Pb share an anion; no two Se share an anion. All the bonds between cations and anions together form isolated groups and sheets.

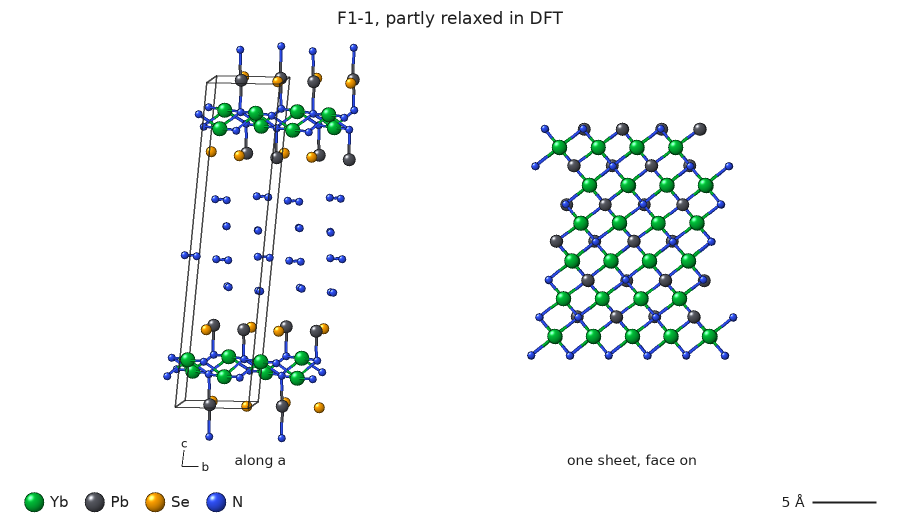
F1-1, partly relaxed in DFT, seen along a (left) and as one sheet, face on (right), with its conventional cell outlined.

Volume 21.43 Å³/atom. Energy 0.0 meV/atom above DFT's lowest, where the learned potential had 0.0 above its own lowest of these.
On the final k-mesh, 4×4×1, the largest force is 0.179 eV/Å.
It is a metal, with 0.382 states per eV and atom at the Fermi level (0.131 up and 0.251 down), whose weight in the atoms' spheres is 80% Yb f, 11% N p and 3% Se p.
The net moment's size is 4.17 μB for the 44 atoms, with N 0.00 to 0.15 and Yb -0.67 to 0.71 in the atoms' spheres.
The relaxation and the bands in r²SCAN+rVV10 took 20919 s on 60 CPU cores (Intel(R) Xeon(R) Processor), not counting earlier runs of it.
The density of states per eV and atom, smeared by 0.1 eV, against the energy in eV from the Fermi level. An orbital's share counts only what lies in the atoms' spheres. Energies with no states are left out. Columns: total, N s, N p, Se p, Yb d, Yb f, Pb s, Pb p, up, down.
-8.0: 0.15 0.01 0.01 0.01 0.00 0.00 0.08 0.00 0.08 0.08
-7.8: 0.26 0.01 0.01 0.01 0.00 0.00 0.13 0.00 0.13 0.13
-7.6: 0.18 0.01 0.02 0.01 0.00 0.00 0.09 0.00 0.09 0.09
-7.4: 0.48 0.00 0.26 0.00 0.00 0.00 0.06 0.00 0.24 0.24
-7.2: 1.16 0.01 0.74 0.00 0.00 0.00 0.06 0.00 0.58 0.58
-7.0: 1.38 0.01 0.97 0.00 0.00 0.00 0.02 0.00 0.69 0.69
-6.8: 0.83 0.00 0.61 0.00 0.00 0.00 0.01 0.00 0.42 0.42
-6.6: 0.05 0.00 0.04 0.00 0.00 0.00 0.00 0.00 0.03 0.03
-6.4: 0.02 0.00 0.01 0.00 0.00 0.00 0.00 0.00 0.01 0.01
-6.2: 0.09 0.01 0.06 0.00 0.00 0.00 0.00 0.00 0.04 0.04
-6.0: 0.27 0.02 0.20 0.00 0.00 0.00 0.00 0.00 0.14 0.14
-5.8: 0.78 0.06 0.56 0.00 0.00 0.00 0.00 0.00 0.39 0.39
-5.6: 0.63 0.05 0.45 0.00 0.00 0.00 0.00 0.00 0.31 0.31
-5.4: 0.06 0.00 0.04 0.00 0.00 0.00 0.00 0.00 0.03 0.03
-5.2: 0.05 0.00 0.00 0.01 0.00 0.00 0.00 0.01 0.03 0.03
-5.0: 0.01 0.00 0.00 0.00 0.00 0.00 0.00 0.00 0.00 0.01
-4.8: 0.01 0.00 0.00 0.00 0.00 0.00 0.00 0.00 0.01 0.00
-4.6: 0.07 0.00 0.01 0.02 0.00 0.00 0.00 0.01 0.04 0.03
-4.4: 0.24 0.00 0.02 0.05 0.00 0.00 0.00 0.02 0.13 0.11
-4.2: 0.24 0.00 0.03 0.05 0.00 0.00 0.00 0.02 0.12 0.12
-4.0: 0.26 0.00 0.03 0.05 0.01 0.00 0.00 0.02 0.13 0.13
-3.8: 0.21 0.00 0.03 0.04 0.01 0.00 0.00 0.01 0.11 0.10
-3.6: 0.27 0.00 0.04 0.05 0.01 0.01 0.00 0.01 0.14 0.13
-3.4: 0.42 0.00 0.07 0.07 0.01 0.03 0.00 0.02 0.25 0.17
-3.2: 0.65 0.00 0.10 0.09 0.02 0.12 0.00 0.03 0.35 0.31
-3.0: 0.95 0.00 0.12 0.09 0.02 0.40 0.01 0.03 0.59 0.36
-2.8: 0.76 0.00 0.12 0.07 0.02 0.28 0.01 0.03 0.44 0.32
-2.6: 0.67 0.00 0.14 0.07 0.03 0.14 0.01 0.03 0.35 0.32
-2.4: 0.86 0.00 0.18 0.09 0.03 0.24 0.01 0.02 0.47 0.39
-2.2: 1.13 0.00 0.22 0.08 0.03 0.48 0.01 0.02 0.66 0.48
-2.0: 1.94 0.00 0.21 0.10 0.03 1.25 0.01 0.01 1.14 0.80
-1.8: 3.49 0.00 0.13 0.10 0.03 2.94 0.01 0.01 2.13 1.36
-1.6: 2.35 0.00 0.13 0.09 0.03 1.84 0.01 0.02 1.14 1.22
-1.4: 1.26 0.00 0.14 0.08 0.02 0.77 0.01 0.02 0.57 0.69
-1.2: 1.01 0.00 0.13 0.08 0.02 0.54 0.01 0.02 0.45 0.55
-1.0: 1.44 0.00 0.09 0.07 0.01 1.06 0.02 0.01 0.54 0.90
-0.8: 1.46 0.00 0.09 0.08 0.02 1.07 0.02 0.01 0.47 0.99
-0.6: 0.77 0.00 0.10 0.07 0.02 0.40 0.02 0.01 0.30 0.48
-0.4: 0.48 0.00 0.08 0.06 0.01 0.17 0.02 0.01 0.22 0.26
-0.2: 0.21 0.00 0.04 0.02 0.01 0.07 0.01 0.00 0.10 0.11
0.0: 0.40 0.00 0.03 0.01 0.01 0.30 0.01 0.00 0.14 0.26
0.2: 0.46 0.00 0.04 0.01 0.01 0.35 0.01 0.00 0.11 0.35
0.4: 0.14 0.00 0.02 0.00 0.00 0.09 0.00 0.00 0.01 0.13
0.6: 0.05 0.00 0.01 0.00 0.00 0.02 0.00 0.00 0.01 0.05
0.8: 0.03 0.00 0.00 0.00 0.00 0.00 0.00 0.01 0.02 0.02
1.0: 0.04 0.00 0.00 0.00 0.00 0.00 0.00 0.01 0.02 0.02
1.2: 0.03 0.00 0.00 0.00 0.00 0.00 0.00 0.01 0.02 0.02
1.4: 0.08 0.00 0.00 0.00 0.00 0.00 0.00 0.02 0.04 0.04
1.6: 0.11 0.00 0.00 0.01 0.01 0.00 0.00 0.03 0.05 0.06
1.8: 0.08 0.00 0.00 0.00 0.00 0.00 0.00 0.02 0.04 0.04
2.0: 0.09 0.00 0.00 0.01 0.01 0.00 0.00 0.02 0.04 0.05
2.2: 0.07 0.00 0.00 0.01 0.01 0.00 0.00 0.02 0.04 0.03
2.4: 0.16 0.00 0.01 0.01 0.01 0.00 0.00 0.03 0.08 0.08
2.6: 0.43 0.00 0.13 0.01 0.02 0.00 0.01 0.04 0.22 0.21
2.8: 0.80 0.00 0.30 0.02 0.03 0.00 0.01 0.06 0.40 0.40
3.0: 0.98 0.00 0.41 0.02 0.04 0.00 0.01 0.05 0.49 0.49
3.2: 0.95 0.00 0.42 0.01 0.05 0.00 0.00 0.04 0.48 0.47
3.4: 0.96 0.00 0.43 0.01 0.05 0.00 0.00 0.04 0.49 0.47
3.6: 0.76 0.01 0.26 0.02 0.07 0.00 0.00 0.05 0.37 0.39
3.8: 0.67 0.01 0.24 0.02 0.05 0.00 0.00 0.05 0.34 0.34
4.0: 0.41 0.00 0.08 0.02 0.05 0.00 0.00 0.05 0.20 0.21
4.2: 0.42 0.00 0.04 0.02 0.06 0.00 0.00 0.06 0.21 0.21
4.4: 0.38 0.01 0.03 0.03 0.05 0.00 0.01 0.05 0.18 0.19
4.6: 0.30 0.00 0.03 0.02 0.05 0.00 0.00 0.04 0.15 0.15
4.8: 0.36 0.00 0.03 0.02 0.07 0.00 0.00 0.04 0.18 0.18
5.0: 0.40 0.00 0.03 0.02 0.09 0.00 0.00 0.04 0.21 0.19
5.2: 0.57 0.01 0.04 0.03 0.11 0.00 0.01 0.07 0.29 0.28
5.4: 0.41 0.00 0.03 0.03 0.07 0.00 0.01 0.06 0.19 0.22
5.6: 0.32 0.00 0.03 0.02 0.07 0.00 0.00 0.03 0.16 0.16
5.8: 0.42 0.01 0.03 0.02 0.10 0.00 0.00 0.03 0.21 0.20
6.0: 0.44 0.00 0.03 0.02 0.11 0.00 0.00 0.04 0.21 0.22
6.2: 0.36 0.00 0.02 0.02 0.08 0.00 0.00 0.03 0.17 0.18
6.4: 0.44 0.00 0.03 0.02 0.11 0.00 0.00 0.04 0.23 0.21
6.6: 0.60 0.01 0.03 0.02 0.16 0.00 0.00 0.04 0.30 0.30
6.8: 0.57 0.01 0.03 0.01 0.14 0.00 0.00 0.02 0.28 0.29
7.0: 0.56 0.02 0.03 0.01 0.14 0.00 0.00 0.02 0.28 0.28
7.2: 0.55 0.01 0.03 0.01 0.15 0.00 0.00 0.03 0.28 0.28
7.4: 0.58 0.01 0.04 0.01 0.15 0.00 0.00 0.02 0.30 0.29
7.6: 0.66 0.01 0.04 0.01 0.18 0.00 0.00 0.02 0.34 0.32

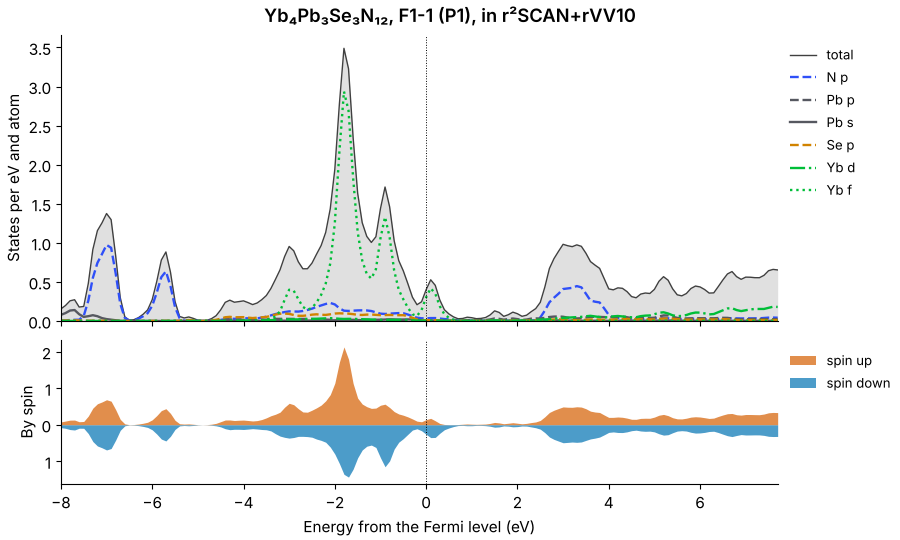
Density of states of F1-1, smeared by 0.1 eV. It is a metal. No bands along a path were calculated for this cell of 44 atoms.

F1-SQS, a special quasirandom structure of polymorph F1, has 44 atoms in the cell that was calculated.
The relaxation didn't finish. Its last structure:
P1; a 6.078, b 6.113, c 26.996, α 85.5, β 85.2, γ 79.0
Yb 0.818 0.287 0.859
Yb 0.402 0.107 0.095
Yb 0.787 0.796 0.912
Yb 0.350 0.580 0.147
Yb 0.296 0.808 0.860
Yb 0.873 0.554 0.096
Yb 0.278 0.286 0.911
Yb 0.891 0.050 0.146
Pb 0.596 0.583 0.733
Pb 0.081 0.576 0.777
Pb 0.166 0.850 0.012
Pb 0.112 0.278 0.229
Pb 0.577 0.073 0.777
Pb 0.585 0.376 0.263
Se 0.666 0.384 0.956
Se 0.588 0.811 0.213
Se 0.149 0.343 0.015
Se 0.082 0.782 0.233
Se 0.077 0.071 0.772
Se 0.672 0.862 0.017
N 0.118 0.640 0.460
N 0.071 0.593 0.634
N 0.619 0.816 0.144
N 0.528 0.551 0.903
N 0.171 0.801 0.450
N 0.622 0.865 0.341
N 0.194 0.275 0.373
N 0.537 0.674 0.541
N 0.137 0.826 0.098
N 0.054 0.549 0.863
N 0.140 0.747 0.632
N 0.704 0.706 0.547
N 0.635 0.142 0.457
N 0.618 0.061 0.635
N 0.123 0.313 0.144
N 0.046 0.034 0.901
N 0.626 0.321 0.448
N 0.041 0.227 0.362
N 0.750 0.788 0.367
N 0.014 0.184 0.542
N 0.630 0.325 0.116
N 0.552 0.049 0.863
N 0.557 0.240 0.627
N 0.194 0.184 0.544
Yb has 4 N at 2.15–2.56 Å; Pb has 0 or 1 N at 2.28–2.32 Å; Se has 0 or 1 N at 1.84–1.86 Å; N–N contacts of 1.10 Å.
By those neighbours, the Yb polyhedra share corners and edges with one another and form sheets; no two Pb share an anion; no two Se share an anion. All the bonds between cations and anions together form isolated groups and sheets.
Volume 22.25 Å³/atom. Energy +122.8 meV/atom above DFT's lowest, where the learned potential had +123.0 above its own lowest of these.
On the final k-mesh, 4×4×1, the largest force is 0.107 eV/Å.
It is a metal, with 0.461 states per eV and atom at the Fermi level (0.124 up and 0.337 down), whose weight in the atoms' spheres is 70% Yb f, 10% Se p, 9% N p and 6% Pb p.
The net moment's size is 4.60 μB for the 44 atoms, with N -0.01 to 0.13 and Yb -0.61 to 0.68 in the atoms' spheres.
The relaxation and the bands in r²SCAN+rVV10 took 22403 s on 60 CPU cores (AMD EPYC), not counting earlier runs of it.

S114, an ordered state, has 22 atoms in the cell that was calculated.
Its relaxation, from the learned potential's structure, with the volume in Å³/atom, the pressure in GPa, the largest force in eV/Å and the energy in meV/atom above the last step's:
21.689 +0.47 0.717 +1.85
21.257 +0.86 0.707 +2.03
21.449 +0.23 0.237 -1.93
21.973 -0.29 0.148 -1.72
21.590 +0.02 0.148 -2.31
21.128 +0.39 0.130 -1.92
21.238 +0.11 0.200 -2.13
21.590 -0.01 0.072 -2.29
21.161 +0.42 0.116 -2.04
21.425 0.00 0.189 -2.34
21.353 -0.13 0.234 0.00
The relaxation didn't finish. Its last structure:
P1; a 3.683, b 6.297, c 20.454, α 84.0, β 87.3, γ 90.0
Yb 0.177 0.786 0.405
Yb 0.128 0.714 0.599
Yb 0.679 0.275 0.403
Yb 0.628 0.215 0.600
Pb 0.707 0.931 0.257
Pb 0.081 0.332 0.746
Pb 0.594 0.831 0.746
Se 0.653 0.579 0.501
Se 0.202 0.552 0.274
Se 0.154 0.084 0.501
N 0.427 0.515 0.946
N 0.397 0.740 0.112
N 0.617 0.865 0.639
N 0.191 0.460 0.362
N 0.573 0.787 0.068
N 0.596 0.455 0.906
N 0.120 0.016 0.947
N 0.090 0.241 0.110
N 0.119 0.366 0.640
N 0.688 0.958 0.362
N 0.918 0.298 0.070
N 0.977 0.956 0.906
Yb has 3 N at 2.25–2.30 Å; Pb has 1 N at 2.16 Å; Se has 0 or 1 N at 1.84 Å; N–N contacts of 1.10 Å.
By those neighbours, the Yb polyhedra share corners with one another and form sheets; no two Pb share an anion; no two Se share an anion. All the bonds between cations and anions together form isolated groups and sheets.

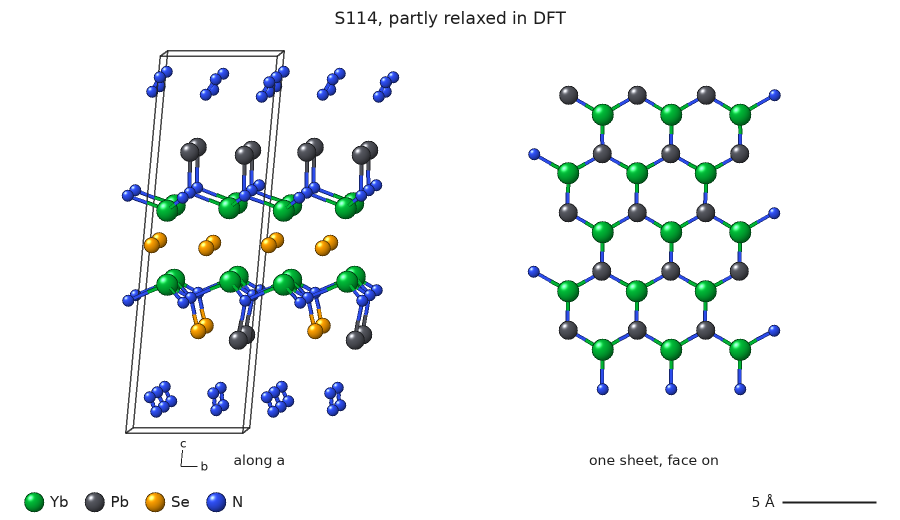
S114, partly relaxed in DFT, seen along a (left) and as one sheet, face on (right), with its conventional cell outlined.

Volume 21.42 Å³/atom. Energy +34.7 meV/atom above DFT's lowest, where the learned potential had +34.9 above its own lowest of these.
On the final k-mesh, 9×6×2, the largest force is 0.109 eV/Å.
It is a metal, with 0.387 states per eV and atom at the Fermi level (0.074 up and 0.313 down), whose weight in the atoms' spheres is 74% Yb f, 10% Se p, 8% N p and 5% Pb p.
The net moment's size is 3.38 μB for the 22 atoms, with N 0.00 to 0.07, Se 0.04 to 0.05 and Yb 0.65 to 0.68 in the atoms' spheres.
The relaxation and the bands in r²SCAN+rVV10 took 35059 s on 16 CPU cores (Intel(R) Xeon(R) Processor @ 2.80GHz), not counting earlier runs of it.
The bands nearest the Fermi level, in eV from it, for the up spin:
Γ: -1.49 -1.46 -1.44 -1.38 -1.37 -1.08 -0.90 -0.76 0.01 0.26 0.36 1.43 1.55 1.81 1.90 2.10
X: -1.47 -1.41 -1.40 -1.30 -1.25 -1.01 -0.70 -0.51 -0.48 0.13 1.54 1.63 1.65 1.73 1.90 1.95
Y: -1.63 -1.60 -1.49 -1.40 -1.39 -1.27 -1.19 -1.15 -0.81 -0.76 -0.06 0.01 0.99 1.37 1.55 1.97
Z: -1.49 -1.46 -1.44 -1.38 -1.37 -1.08 -0.90 -0.76 0.01 0.26 0.36 1.43 1.55 1.79 1.93 2.10
R_2: -1.53 -1.49 -1.48 -1.45 -1.42 -1.31 -1.28 -0.87 -0.80 -0.79 -0.76 -0.69 1.64 1.88 1.90 2.08
T_2: -1.63 -1.60 -1.49 -1.40 -1.39 -1.27 -1.19 -1.15 -0.81 -0.76 -0.06 0.01 0.99 1.37 1.55 1.97
U_2: -1.47 -1.41 -1.40 -1.30 -1.25 -1.01 -0.70 -0.51 -0.48 0.13 1.55 1.60 1.67 1.72 1.92 1.95
V_2: -1.53 -1.49 -1.48 -1.45 -1.42 -1.31 -1.28 -0.87 -0.80 -0.79 -0.76 -0.69 1.64 1.88 1.90 2.08
0.5 of the way from Γ to X: -1.53 -1.44 -1.42 -1.33 -1.07 -0.89 -0.86 -0.59 -0.16 -0.13 0.22 1.50 1.69 1.81 1.97 2.07
0.5 of the way from Y to Γ: -1.55 -1.50 -1.47 -1.40 -1.33 -1.11 -1.06 -0.73 -0.67 -0.52 -0.33 0.83 1.68 1.76 1.90 2.06
0.5 of the way from Γ to Z: -1.49 -1.46 -1.44 -1.38 -1.37 -1.08 -0.90 -0.76 0.01 0.26 0.36 1.43 1.55 1.80 1.92 2.10
0.5 of the way from R_2 to Γ: -1.50 -1.48 -1.45 -1.40 -1.33 -1.21 -1.10 -0.84 -0.56 -0.46 -0.07 1.45 1.56 1.75 1.83 1.96
0.5 of the way from Γ to T_2: -1.55 -1.50 -1.47 -1.40 -1.33 -1.11 -1.06 -0.73 -0.67 -0.52 -0.33 0.83 1.68 1.76 1.91 2.07
0.5 of the way from U_2 to Γ: -1.53 -1.44 -1.42 -1.33 -1.07 -0.89 -0.86 -0.59 -0.16 -0.13 0.22 1.50 1.69 1.82 1.96 2.07
0.5 of the way from Γ to V_2: -1.50 -1.48 -1.46 -1.40 -1.33 -1.21 -1.09 -0.83 -0.55 -0.46 -0.07 1.44 1.57 1.78 1.89 1.98
The bands nearest the Fermi level, in eV from it, for the down spin:
Γ: -0.82 -0.81 -0.77 -0.72 -0.72 -0.69 -0.64 -0.14 0.04 0.18 0.20 0.27 0.52 0.56 1.43 1.55
X: -0.79 -0.76 -0.70 -0.66 -0.66 -0.64 -0.45 -0.26 -0.01 0.08 0.17 0.29 0.43 1.55 1.64 1.68
Y: -0.82 -0.81 -0.81 -0.75 -0.75 -0.73 -0.69 -0.61 -0.55 -0.30 -0.25 0.04 0.21 0.37 0.40 1.05
Z: -0.82 -0.81 -0.77 -0.72 -0.72 -0.69 -0.64 -0.14 0.04 0.18 0.20 0.27 0.52 0.56 1.44 1.55
R_2: -0.83 -0.83 -0.81 -0.80 -0.77 -0.73 -0.73 -0.69 -0.61 -0.51 -0.48 0.07 0.08 0.17 0.18 1.68
T_2: -0.82 -0.81 -0.81 -0.75 -0.75 -0.73 -0.69 -0.61 -0.55 -0.30 -0.25 0.04 0.21 0.37 0.40 1.05
U_2: -0.79 -0.76 -0.70 -0.66 -0.66 -0.64 -0.45 -0.26 -0.01 0.08 0.17 0.29 0.43 1.56 1.62 1.69
V_2: -0.83 -0.83 -0.81 -0.80 -0.77 -0.73 -0.73 -0.69 -0.61 -0.51 -0.48 0.07 0.08 0.17 0.18 1.68
0.5 of the way from Γ to X: -0.79 -0.78 -0.74 -0.69 -0.68 -0.60 -0.44 -0.33 0.01 0.04 0.17 0.28 0.38 0.39 1.50 1.69
0.5 of the way from Y to Γ: -0.81 -0.79 -0.77 -0.74 -0.71 -0.65 -0.59 -0.52 -0.51 -0.40 0.07 0.17 0.26 0.33 0.92 1.69
0.5 of the way from Γ to Z: -0.82 -0.81 -0.77 -0.72 -0.72 -0.69 -0.64 -0.14 0.04 0.18 0.20 0.27 0.52 0.56 1.43 1.55
0.5 of the way from R_2 to Γ: -0.81 -0.78 -0.76 -0.74 -0.72 -0.69 -0.63 -0.49 -0.32 -0.30 0.06 0.14 0.30 0.38 1.49 1.59
0.5 of the way from Γ to T_2: -0.81 -0.79 -0.77 -0.74 -0.71 -0.65 -0.59 -0.52 -0.51 -0.40 0.07 0.17 0.26 0.33 0.92 1.69
0.5 of the way from U_2 to Γ: -0.79 -0.78 -0.74 -0.69 -0.68 -0.60 -0.44 -0.33 0.01 0.04 0.17 0.28 0.38 0.39 1.50 1.69
0.5 of the way from Γ to V_2: -0.81 -0.78 -0.75 -0.74 -0.72 -0.69 -0.63 -0.49 -0.32 -0.30 0.06 0.13 0.30 0.38 1.48 1.60
The density of states per eV and atom, smeared by 0.1 eV, against the energy in eV from the Fermi level. An orbital's share counts only what lies in the atoms' spheres. Energies with no states are left out. Columns: total, N s, N p, Se p, Yb d, Yb f, Pb s, Pb p, up, down.
-8.0: 0.96 0.01 0.61 0.00 0.00 0.00 0.07 0.00 0.48 0.48
-7.8: 1.11 0.01 0.72 0.00 0.00 0.00 0.08 0.00 0.56 0.55
-7.6: 0.48 0.01 0.21 0.00 0.00 0.00 0.11 0.00 0.24 0.24
-7.4: 0.16 0.01 0.03 0.00 0.00 0.00 0.07 0.00 0.08 0.09
-7.2: 0.21 0.01 0.07 0.00 0.00 0.00 0.07 0.00 0.11 0.11
-7.0: 0.35 0.02 0.17 0.00 0.00 0.00 0.08 0.00 0.18 0.18
-6.8: 0.68 0.05 0.46 0.00 0.00 0.00 0.03 0.00 0.34 0.34
-6.6: 0.77 0.06 0.55 0.00 0.00 0.00 0.01 0.00 0.38 0.38
-6.4: 0.09 0.01 0.07 0.00 0.00 0.00 0.00 0.00 0.05 0.05
-5.2: 0.06 0.00 0.02 0.01 0.00 0.00 0.00 0.00 0.04 0.02
-5.0: 0.19 0.00 0.05 0.04 0.00 0.00 0.00 0.00 0.11 0.09
-4.8: 0.30 0.00 0.07 0.07 0.00 0.00 0.01 0.01 0.16 0.14
-4.6: 0.21 0.00 0.05 0.04 0.00 0.00 0.00 0.00 0.10 0.11
-4.4: 0.22 0.00 0.04 0.05 0.01 0.00 0.00 0.00 0.12 0.10
-4.2: 0.32 0.00 0.06 0.07 0.01 0.00 0.00 0.00 0.15 0.17
-4.0: 0.26 0.00 0.04 0.06 0.01 0.00 0.00 0.00 0.13 0.12
-3.8: 0.32 0.00 0.05 0.07 0.01 0.01 0.00 0.01 0.17 0.16
-3.6: 0.32 0.00 0.06 0.07 0.01 0.01 0.00 0.01 0.18 0.15
-3.4: 0.39 0.00 0.06 0.08 0.01 0.02 0.00 0.01 0.19 0.20
-3.2: 0.29 0.00 0.04 0.07 0.01 0.02 0.00 0.01 0.13 0.16
-3.0: 0.51 0.00 0.05 0.07 0.01 0.22 0.00 0.01 0.43 0.09
-2.8: 0.73 0.00 0.07 0.08 0.02 0.34 0.00 0.02 0.52 0.21
-2.6: 0.83 0.00 0.17 0.06 0.03 0.24 0.01 0.04 0.53 0.30
-2.4: 1.02 0.00 0.26 0.06 0.05 0.24 0.01 0.04 0.61 0.40
-2.2: 1.30 0.00 0.30 0.08 0.05 0.41 0.01 0.06 0.66 0.64
-2.0: 1.28 0.00 0.18 0.09 0.03 0.65 0.01 0.04 0.69 0.59
-1.8: 2.21 0.00 0.05 0.07 0.01 1.93 0.00 0.01 1.75 0.46
-1.6: 3.25 0.00 0.07 0.05 0.02 2.92 0.00 0.02 2.17 1.08
-1.4: 1.74 0.00 0.13 0.04 0.03 1.31 0.00 0.03 0.81 0.93
-1.2: 0.86 0.00 0.10 0.05 0.01 0.51 0.00 0.02 0.36 0.50
-1.0: 1.08 0.00 0.09 0.08 0.01 0.71 0.00 0.02 0.29 0.79
-0.8: 1.75 0.00 0.09 0.08 0.01 1.36 0.00 0.02 0.25 1.49
-0.6: 1.05 0.00 0.09 0.06 0.01 0.68 0.00 0.03 0.20 0.85
-0.4: 0.41 0.00 0.06 0.05 0.01 0.15 0.00 0.03 0.15 0.26
-0.2: 0.26 0.00 0.03 0.04 0.00 0.09 0.00 0.02 0.11 0.15
0.0: 0.42 0.00 0.02 0.03 0.00 0.27 0.00 0.01 0.07 0.35
0.2: 0.44 0.00 0.03 0.03 0.01 0.29 0.00 0.02 0.06 0.38
0.4: 0.29 0.00 0.02 0.02 0.00 0.15 0.00 0.02 0.05 0.24
0.6: 0.07 0.00 0.01 0.01 0.00 0.03 0.00 0.01 0.00 0.07
0.8: 0.04 0.00 0.00 0.00 0.00 0.00 0.00 0.01 0.02 0.01
1.0: 0.10 0.00 0.01 0.00 0.00 0.00 0.00 0.02 0.05 0.05
1.2: 0.08 0.00 0.01 0.01 0.00 0.00 0.00 0.02 0.04 0.04
1.4: 0.16 0.00 0.04 0.01 0.00 0.00 0.00 0.02 0.08 0.08
1.6: 0.35 0.00 0.13 0.01 0.00 0.00 0.01 0.04 0.18 0.18
1.8: 0.57 0.00 0.29 0.01 0.00 0.00 0.00 0.02 0.28 0.28
2.0: 0.82 0.00 0.42 0.01 0.00 0.00 0.00 0.02 0.41 0.41
2.2: 0.71 0.00 0.36 0.01 0.01 0.00 0.00 0.03 0.35 0.36
2.4: 0.83 0.00 0.44 0.01 0.01 0.00 0.00 0.03 0.42 0.41
2.6: 0.72 0.00 0.37 0.01 0.01 0.00 0.01 0.03 0.35 0.36
2.8: 0.31 0.00 0.12 0.00 0.01 0.00 0.00 0.03 0.16 0.16
3.0: 0.25 0.01 0.05 0.01 0.01 0.00 0.00 0.03 0.14 0.12
3.2: 0.25 0.01 0.03 0.02 0.02 0.00 0.00 0.03 0.12 0.13
3.4: 0.24 0.00 0.02 0.02 0.03 0.00 0.00 0.03 0.12 0.12
3.6: 0.33 0.01 0.03 0.02 0.04 0.00 0.01 0.04 0.17 0.16
3.8: 0.45 0.01 0.04 0.02 0.06 0.00 0.01 0.06 0.23 0.22
4.0: 0.50 0.01 0.03 0.01 0.08 0.00 0.01 0.06 0.26 0.24
4.2: 0.47 0.00 0.03 0.01 0.10 0.00 0.00 0.05 0.24 0.24
4.4: 0.41 0.01 0.03 0.01 0.08 0.00 0.00 0.04 0.19 0.21
4.6: 0.33 0.00 0.03 0.01 0.06 0.00 0.00 0.04 0.16 0.16
4.8: 0.42 0.01 0.04 0.01 0.08 0.00 0.00 0.04 0.21 0.21
5.0: 0.47 0.01 0.05 0.01 0.08 0.00 0.01 0.05 0.24 0.23
5.2: 0.54 0.01 0.04 0.02 0.11 0.00 0.01 0.05 0.28 0.26
5.4: 0.61 0.01 0.04 0.02 0.16 0.00 0.01 0.03 0.32 0.29
5.6: 0.59 0.01 0.03 0.02 0.17 0.00 0.01 0.02 0.30 0.30
5.8: 0.61 0.01 0.03 0.01 0.19 0.00 0.01 0.03 0.29 0.31
6.0: 0.43 0.01 0.02 0.01 0.13 0.00 0.00 0.03 0.20 0.23
6.2: 0.49 0.01 0.03 0.01 0.16 0.00 0.00 0.03 0.25 0.23
6.4: 0.52 0.01 0.03 0.01 0.16 0.00 0.00 0.03 0.24 0.28

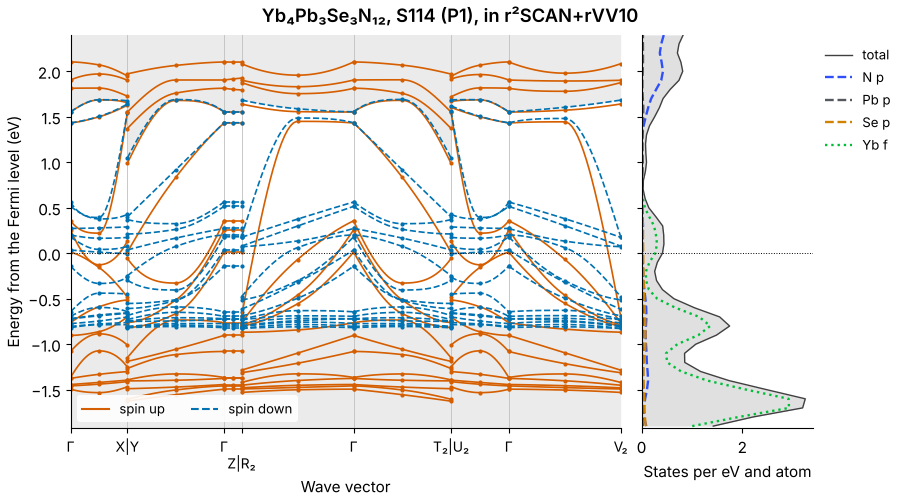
Bands and density of states of S114, in its cell of 22 atoms. It is a metal. Dots are calculated levels and lines join them in order of energy; only 16 bands round the Fermi level were kept for each spin, and any others lie in the grey areas.

S14, an ordered state of polymorph S25, has 44 atoms in the cell that was calculated.
Its relaxation, from the learned potential's structure, with the volume in Å³/atom, the pressure in GPa, the largest force in eV/Å and the energy in meV/atom above the last step's:
21.930 +0.43 0.361 +1.33
21.930 +0.47 0.335 +1.49
22.255 +0.23 0.321 +1.52
21.630 +0.60 0.270 +1.22
21.698 +0.05 0.291 +1.11
21.698 -0.02 0.301 +1.51
22.031 -0.28 0.316 +1.56
22.027 -0.23 0.086 +0.24
22.268 -0.12 0.146 +0.78
22.244 -0.09 0.203 +0.35
22.017 +0.12 0.202 +0.42
22.027 -0.23 0.137 +0.29
21.700 +0.03 0.123 +0.18
21.700 +0.05 0.117 +0.23
22.029 -0.23 0.123 +0.29
21.987 -0.15 0.170 0.00
The relaxation didn't finish. Its last structure:
P1; a 6.111, b 6.115, c 26.477, α 87.8, β 85.0, γ 79.0
Yb 0.877 0.628 0.856
Yb 0.044 0.853 0.097
Yb 0.361 0.622 0.901
Yb 0.528 0.848 0.143
Yb 0.377 0.126 0.857
Yb 0.544 0.352 0.095
Yb 0.862 0.123 0.900
Yb 0.027 0.349 0.143
Pb 0.160 0.884 0.765
Pb 0.580 0.864 0.995
Pb 0.249 0.584 0.233
Pb 0.657 0.387 0.765
Pb 0.077 0.365 0.995
Pb 0.741 0.092 0.233
Se 0.146 0.373 0.772
Se 0.579 0.361 0.986
Se 0.223 0.067 0.230
Se 0.670 0.897 0.771
Se 0.085 0.870 0.988
Se 0.770 0.613 0.232
N 0.532 0.779 0.464
N 0.549 0.874 0.628
N 0.281 0.594 0.140
N 0.111 0.374 0.904
N 0.119 0.837 0.554
N 0.967 0.891 0.358
N 0.118 0.891 0.377
N 0.961 0.812 0.540
N 0.293 0.104 0.101
N 0.131 0.875 0.854
N 0.516 0.713 0.644
N 0.561 0.943 0.450
N 0.029 0.277 0.464
N 0.040 0.361 0.626
N 0.774 0.101 0.140
N 0.612 0.874 0.904
N 0.616 0.343 0.553
N 0.475 0.387 0.358
N 0.631 0.405 0.375
N 0.461 0.311 0.540
N 0.794 0.603 0.101
N 0.625 0.379 0.854
N 0.013 0.205 0.645
N 0.065 0.439 0.451
Yb has 4 N at 2.24–2.38 Å; Pb has 1 N at 2.36–2.44 Å; N–N contacts of 1.10 Å.
By those neighbours, the Yb polyhedra share corners and edges with one another and form sheets; no two Pb share an anion; no two Se share an anion. All the bonds between cations and anions together form isolated groups and sheets.

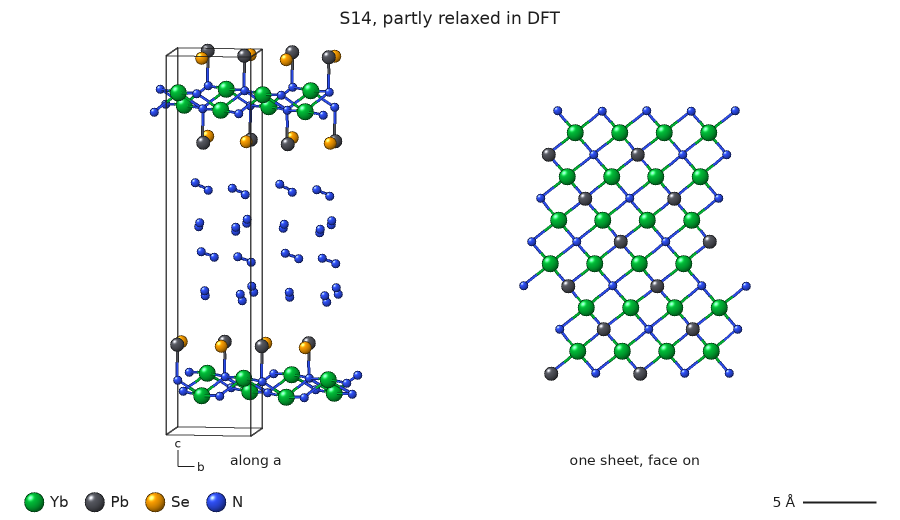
S14, partly relaxed in DFT, seen along a (left) and as one sheet, face on (right), with its conventional cell outlined.

Volume 21.99 Å³/atom. Energy +6.5 meV/atom above DFT's lowest, where the learned potential had +1.1 above its own lowest of these.
On the final k-mesh, 4×4×1, the largest force is 0.149 eV/Å.
It is a metal, with 0.343 states per eV and atom at the Fermi level (0.158 up and 0.185 down), whose weight in the atoms' spheres is 78% Yb f, 11% N p and 6% Se p.
The net moment's size is 2.30 μB for the 44 atoms, with N -0.03 to 0.22 and Yb -0.72 to 0.76 in the atoms' spheres.
The relaxation and the bands in r²SCAN+rVV10 took 10598 s on 60 CPU cores (Intel(R) Xeon(R) Processor), not counting earlier runs of it.
The density of states per eV and atom, smeared by 0.1 eV, against the energy in eV from the Fermi level. An orbital's share counts only what lies in the atoms' spheres. Energies with no states are left out. Columns: total, N s, N p, Se p, Yb d, Yb f, Pb s, Pb p, up, down.
-8.0: 0.23 0.01 0.01 0.01 0.00 0.00 0.12 0.00 0.11 0.11
-7.8: 0.33 0.01 0.02 0.01 0.00 0.00 0.17 0.00 0.17 0.16
-7.6: 0.40 0.01 0.14 0.01 0.00 0.00 0.11 0.00 0.20 0.20
-7.4: 1.04 0.01 0.65 0.00 0.00 0.00 0.07 0.00 0.52 0.52
-7.2: 1.35 0.01 0.91 0.00 0.00 0.00 0.05 0.00 0.67 0.67
-7.0: 1.11 0.00 0.80 0.00 0.00 0.00 0.02 0.00 0.55 0.56
-6.8: 0.20 0.00 0.14 0.00 0.00 0.00 0.01 0.00 0.10 0.10
-6.6: 0.01 0.00 0.01 0.00 0.00 0.00 0.00 0.00 0.01 0.01
-6.4: 0.06 0.00 0.04 0.00 0.00 0.00 0.00 0.00 0.03 0.03
-6.2: 0.21 0.01 0.15 0.00 0.00 0.00 0.00 0.00 0.10 0.10
-6.0: 0.61 0.05 0.44 0.00 0.00 0.00 0.00 0.00 0.30 0.30
-5.8: 0.74 0.06 0.53 0.00 0.00 0.00 0.00 0.00 0.37 0.37
-5.6: 0.19 0.02 0.14 0.00 0.00 0.00 0.00 0.00 0.09 0.09
-5.4: 0.01 0.00 0.00 0.00 0.00 0.00 0.00 0.00 0.00 0.00
-5.2: 0.01 0.00 0.00 0.00 0.00 0.00 0.00 0.00 0.00 0.00
-5.0: 0.01 0.00 0.00 0.00 0.00 0.00 0.00 0.00 0.01 0.01
-4.8: 0.05 0.00 0.00 0.01 0.00 0.00 0.00 0.00 0.02 0.02
-4.6: 0.03 0.00 0.00 0.01 0.00 0.00 0.00 0.00 0.01 0.01
-4.4: 0.06 0.00 0.00 0.01 0.00 0.00 0.00 0.01 0.03 0.03
-4.2: 0.15 0.00 0.01 0.03 0.00 0.00 0.00 0.01 0.08 0.07
-4.0: 0.28 0.00 0.04 0.05 0.01 0.00 0.00 0.02 0.14 0.14
-3.8: 0.22 0.00 0.03 0.04 0.01 0.01 0.00 0.01 0.12 0.10
-3.6: 0.35 0.00 0.04 0.07 0.01 0.02 0.00 0.02 0.17 0.18
-3.4: 0.38 0.00 0.05 0.06 0.01 0.06 0.00 0.02 0.21 0.17
-3.2: 0.76 0.00 0.08 0.08 0.01 0.30 0.00 0.03 0.38 0.37
-3.0: 0.87 0.00 0.09 0.09 0.02 0.38 0.01 0.02 0.49 0.38
-2.8: 0.56 0.00 0.09 0.07 0.02 0.14 0.00 0.02 0.30 0.26
-2.6: 0.66 0.00 0.14 0.07 0.03 0.14 0.01 0.03 0.35 0.32
-2.4: 0.87 0.00 0.17 0.08 0.03 0.28 0.01 0.03 0.47 0.41
-2.2: 1.39 0.00 0.20 0.09 0.03 0.73 0.01 0.02 0.73 0.66
-2.0: 2.47 0.00 0.16 0.10 0.03 1.86 0.01 0.02 1.23 1.24
-1.8: 3.19 0.00 0.15 0.10 0.03 2.60 0.01 0.02 1.82 1.37
-1.6: 1.92 0.00 0.16 0.10 0.03 1.33 0.01 0.02 1.04 0.88
-1.4: 1.17 0.00 0.16 0.08 0.03 0.64 0.01 0.02 0.60 0.58
-1.2: 1.12 0.00 0.16 0.08 0.03 0.59 0.01 0.02 0.54 0.58
-1.0: 1.52 0.00 0.13 0.08 0.02 1.06 0.02 0.01 0.76 0.76
-0.8: 1.43 0.00 0.12 0.08 0.02 0.98 0.02 0.01 0.52 0.92
-0.6: 0.89 0.00 0.14 0.08 0.02 0.42 0.02 0.01 0.37 0.53
-0.4: 0.54 0.00 0.11 0.07 0.02 0.18 0.02 0.01 0.24 0.30
-0.2: 0.32 0.00 0.07 0.04 0.01 0.11 0.01 0.00 0.14 0.18
0.0: 0.32 0.00 0.03 0.01 0.00 0.23 0.00 0.00 0.16 0.17
0.2: 0.42 0.00 0.03 0.01 0.01 0.34 0.00 0.00 0.17 0.25
0.4: 0.20 0.00 0.02 0.01 0.00 0.14 0.00 0.00 0.03 0.17
0.6: 0.03 0.00 0.01 0.00 0.00 0.02 0.00 0.00 0.00 0.03
0.8: 0.03 0.00 0.01 0.00 0.00 0.02 0.00 0.00 0.00 0.03
1.0: 0.02 0.00 0.00 0.00 0.00 0.00 0.00 0.00 0.01 0.01
1.2: 0.05 0.00 0.00 0.00 0.00 0.00 0.00 0.01 0.03 0.02
1.4: 0.10 0.00 0.01 0.00 0.01 0.00 0.00 0.03 0.05 0.05
1.6: 0.10 0.00 0.00 0.00 0.00 0.00 0.00 0.03 0.05 0.05
1.8: 0.04 0.00 0.00 0.00 0.00 0.00 0.00 0.01 0.02 0.02
2.0: 0.09 0.00 0.00 0.00 0.00 0.00 0.00 0.03 0.04 0.04
2.2: 0.11 0.00 0.01 0.00 0.01 0.00 0.00 0.03 0.06 0.05
2.4: 0.29 0.00 0.07 0.01 0.01 0.00 0.00 0.04 0.14 0.14
2.6: 0.69 0.00 0.26 0.01 0.03 0.00 0.00 0.05 0.35 0.34
2.8: 1.01 0.00 0.40 0.02 0.03 0.00 0.01 0.07 0.50 0.51
3.0: 0.99 0.00 0.44 0.02 0.03 0.00 0.00 0.05 0.49 0.50
3.2: 0.90 0.00 0.44 0.01 0.03 0.00 0.00 0.03 0.45 0.45
3.4: 0.80 0.00 0.34 0.02 0.04 0.00 0.00 0.05 0.40 0.40
3.6: 0.63 0.00 0.18 0.02 0.05 0.00 0.00 0.07 0.31 0.31
3.8: 0.55 0.01 0.13 0.02 0.05 0.00 0.01 0.07 0.27 0.27
4.0: 0.32 0.00 0.05 0.01 0.04 0.00 0.00 0.04 0.16 0.16
4.2: 0.37 0.01 0.04 0.02 0.05 0.00 0.01 0.05 0.19 0.18
4.4: 0.35 0.00 0.03 0.03 0.04 0.00 0.01 0.05 0.17 0.18
4.6: 0.29 0.00 0.02 0.02 0.05 0.00 0.00 0.04 0.14 0.15
4.8: 0.36 0.00 0.02 0.03 0.06 0.00 0.00 0.06 0.18 0.18
5.0: 0.49 0.00 0.03 0.04 0.09 0.00 0.01 0.05 0.24 0.24
5.2: 0.47 0.00 0.03 0.03 0.10 0.00 0.01 0.05 0.24 0.23
5.4: 0.43 0.00 0.03 0.02 0.10 0.00 0.00 0.04 0.22 0.21
5.6: 0.46 0.00 0.02 0.02 0.10 0.00 0.00 0.04 0.22 0.23
5.8: 0.37 0.00 0.02 0.02 0.09 0.00 0.00 0.03 0.18 0.19
6.0: 0.40 0.00 0.02 0.02 0.09 0.00 0.00 0.04 0.20 0.20
6.2: 0.49 0.01 0.03 0.02 0.11 0.00 0.00 0.05 0.24 0.24
6.4: 0.40 0.01 0.02 0.02 0.10 0.00 0.00 0.03 0.20 0.20
6.6: 0.37 0.01 0.02 0.01 0.09 0.00 0.00 0.03 0.18 0.18
6.8: 0.59 0.01 0.03 0.02 0.15 0.00 0.00 0.04 0.30 0.29
7.0: 0.60 0.01 0.04 0.01 0.16 0.00 0.00 0.03 0.30 0.30
7.2: 0.54 0.01 0.03 0.01 0.14 0.00 0.00 0.02 0.27 0.27
7.4: 0.54 0.01 0.03 0.01 0.13 0.00 0.00 0.02 0.26 0.28
7.6: 0.51 0.01 0.03 0.01 0.12 0.00 0.00 0.02 0.25 0.26
7.8: 0.60 0.01 0.04 0.01 0.12 0.00 0.00 0.02 0.30 0.30
8.0: 0.56 0.01 0.04 0.01 0.13 0.00 0.00 0.02 0.28 0.28

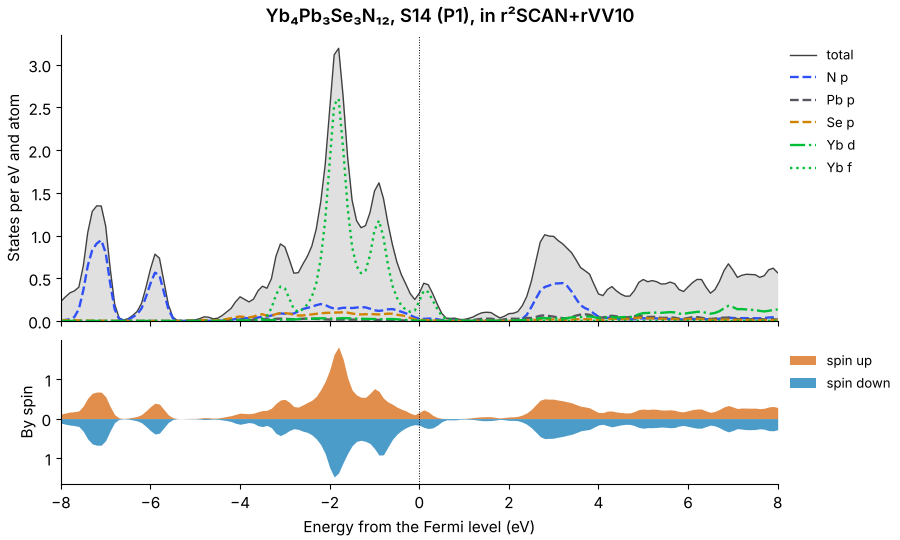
Density of states of S14, smeared by 0.1 eV. It is a metal. No bands along a path were calculated for this cell of 44 atoms.

S17, an ordered state, has 22 atoms in the cell that was calculated.
Its relaxation, from the learned potential's structure, with the volume in Å³/atom, the pressure in GPa, the largest force in eV/Å and the energy in meV/atom above the last step's:
22.074 +0.52 0.324 +3.64
22.517 +0.12 0.281 +1.73
22.517 +0.13 0.274 +1.76
22.068 +0.51 0.261 +1.63
21.839 +0.38 0.390 +0.46
22.320 -0.05 0.140 +0.19
22.644 -0.03 0.114 +0.54
23.001 +0.05 0.147 +1.43
22.320 -0.05 0.211 -0.08
21.875 +0.31 0.357 +0.09
22.758 -0.30 0.210 +0.29
22.532 -0.19 0.058 -0.30
22.532 -0.15 0.112 +2.17
22.083 +0.16 0.058 -0.50
21.644 +0.51 0.303 -0.06
22.083 +0.17 0.064 +0.71
21.643 +0.54 0.176 0.00
The relaxation didn't finish. Its last structure:
P1; a 3.886, b 4.687, c 26.145, α 90.8, β 90.3, γ 90.0
Yb 0.222 0.633 0.857
Yb 0.714 0.653 0.145
Yb 0.723 0.136 0.904
Yb 0.213 0.151 0.100
Pb 0.218 0.126 0.766
Pb 0.209 0.646 0.005
Pb 0.716 0.160 0.237
Se 0.216 0.657 0.230
Se 0.718 0.626 0.770
Se 0.710 0.148 0.013
N 0.658 0.768 0.353
N 0.161 0.506 0.646
N 0.212 0.654 0.097
N 0.725 0.637 0.899
N 0.651 0.198 0.558
N 0.152 0.078 0.439
N 0.302 0.275 0.441
N 0.801 0.999 0.556
N 0.714 0.154 0.147
N 0.221 0.133 0.859
N 0.279 0.718 0.645
N 0.783 0.558 0.353
Yb has 4 N at 2.24–2.36 Å; Pb has 1 N at 2.36–2.42 Å; N–N contacts of 1.10 Å.
By those neighbours, the Yb polyhedra share corners and edges with one another and form sheets; no two Pb share an anion; no two Se share an anion. All the bonds between cations and anions together form isolated groups and sheets.

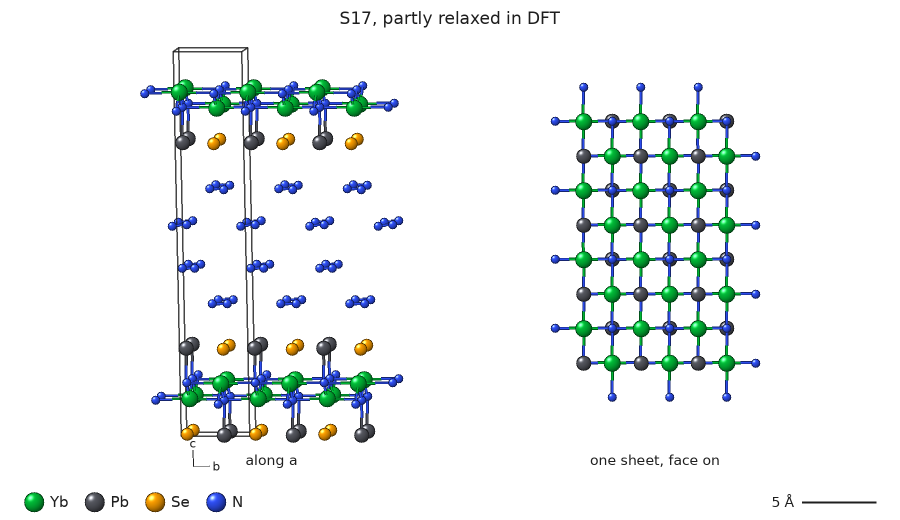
S17, partly relaxed in DFT, seen along a (left) and as one sheet, face on (right), with its conventional cell outlined.

Volume 21.64 Å³/atom. Energy +8.7 meV/atom above DFT's lowest, where the learned potential had +1.4 above its own lowest of these.
On the final k-mesh, 9×7×2, the largest force is 0.092 eV/Å.
It is a metal, with 0.347 states per eV and atom at the Fermi level (0.110 up and 0.237 down), whose weight in the atoms' spheres is 81% Yb f, 9% N p and 5% Se p.
The net moment's size is 2.04 μB for the 22 atoms, with N 0.00 to 0.24 and Yb -0.72 to 0.76 in the atoms' spheres.
The relaxation and the bands in r²SCAN+rVV10 took 35156 s on 16 CPU cores (AMD EPYC), not counting earlier runs of it.
The bands nearest the Fermi level, in eV from it, for the up spin:
Γ: -1.13 -0.93 -0.89 -0.83 -0.82 -0.63 -0.34 -0.07 0.25 0.33 2.36 2.42 2.72 2.77 2.95 2.99
X: -1.07 -1.02 -1.00 -0.81 -0.75 -0.74 -0.17 0.12 0.13 0.21 1.58 2.06 2.17 2.40 2.65 2.67
Y: -0.88 -0.87 -0.85 -0.85 -0.79 -0.75 -0.65 -0.44 -0.31 0.10 0.83 0.90 1.09 1.24 1.25 1.25
Z: -1.13 -0.93 -0.89 -0.83 -0.82 -0.63 -0.34 -0.07 0.25 0.33 2.37 2.41 2.72 2.77 2.94 3.00
R_2: -1.35 -1.29 -1.28 -1.23 -1.19 -0.98 -0.92 -0.76 -0.68 -0.01 2.66 2.82 2.91 2.95 2.99 3.01
T_2: -0.88 -0.87 -0.85 -0.85 -0.79 -0.75 -0.65 -0.44 -0.31 0.10 0.83 0.90 1.09 1.24 1.25 1.25
U_2: -1.07 -1.02 -1.00 -0.81 -0.75 -0.74 -0.17 0.12 0.13 0.21 1.58 2.06 2.17 2.40 2.65 2.67
V_2: -1.35 -1.29 -1.28 -1.23 -1.19 -0.98 -0.92 -0.76 -0.68 -0.01 2.66 2.82 2.91 2.95 2.99 3.01
0.5 of the way from Γ to X: -1.18 -1.02 -1.00 -0.94 -0.83 -0.81 -0.77 -0.72 -0.51 0.19 2.36 2.41 2.60 2.63 2.78 2.93
0.5 of the way from Y to Γ: -1.05 -0.99 -0.82 -0.73 -0.51 -0.36 -0.35 -0.29 -0.19 0.30 2.32 2.50 2.53 2.58 2.65 2.69
0.5 of the way from Γ to Z: -1.13 -0.93 -0.89 -0.83 -0.82 -0.63 -0.34 -0.07 0.25 0.33 2.37 2.42 2.72 2.77 2.95 3.00
0.5 of the way from R_2 to Γ: -1.13 -1.05 -1.00 -0.96 -0.92 -0.79 -0.70 -0.64 -0.44 0.11 1.99 2.06 2.21 2.61 2.65 2.75
0.5 of the way from Γ to T_2: -1.05 -0.99 -0.82 -0.73 -0.51 -0.36 -0.35 -0.29 -0.19 0.30 2.32 2.50 2.53 2.59 2.65 2.69
0.5 of the way from U_2 to Γ: -1.18 -1.02 -1.00 -0.94 -0.83 -0.81 -0.77 -0.72 -0.51 0.19 2.36 2.40 2.60 2.63 2.78 2.94
0.5 of the way from Γ to V_2: -1.12 -1.05 -0.99 -0.95 -0.93 -0.78 -0.70 -0.64 -0.44 0.11 2.00 2.06 2.19 2.61 2.65 2.70
The bands nearest the Fermi level, in eV from it, for the down spin:
Γ: -0.74 -0.72 -0.67 -0.58 -0.49 -0.46 -0.33 -0.26 0.37 0.51 0.90 2.37 2.42 2.75 2.77 2.96
X: -0.80 -0.79 -0.75 -0.70 -0.67 -0.12 0.06 0.08 0.12 0.17 0.26 1.62 2.09 2.17 2.42 2.65
Y: -0.84 -0.68 -0.65 -0.61 -0.58 -0.49 -0.17 0.11 0.12 0.14 0.29 0.90 0.93 1.09 1.26 1.27
Z: -0.74 -0.72 -0.67 -0.58 -0.49 -0.46 -0.33 -0.26 0.37 0.51 0.90 2.37 2.42 2.75 2.77 2.95
R_2: -0.95 -0.87 -0.86 -0.82 -0.78 -0.67 -0.63 -0.22 0.03 0.09 0.18 2.68 2.82 2.91 2.95 3.00
T_2: -0.84 -0.68 -0.65 -0.61 -0.58 -0.49 -0.17 0.11 0.12 0.14 0.29 0.90 0.93 1.09 1.26 1.27
U_2: -0.80 -0.79 -0.75 -0.70 -0.67 -0.12 0.06 0.08 0.12 0.17 0.26 1.62 2.09 2.17 2.42 2.65
V_2: -0.95 -0.87 -0.86 -0.82 -0.78 -0.67 -0.63 -0.22 0.03 0.09 0.18 2.68 2.82 2.91 2.95 3.00
0.5 of the way from Γ to X: -0.84 -0.80 -0.76 -0.76 -0.67 -0.59 -0.54 -0.49 0.17 0.22 0.26 2.39 2.42 2.60 2.63 2.79
0.5 of the way from Y to Γ: -0.74 -0.65 -0.58 -0.40 -0.33 -0.28 -0.26 -0.03 0.35 0.35 0.55 2.37 2.51 2.53 2.58 2.65
0.5 of the way from Γ to Z: -0.74 -0.72 -0.67 -0.58 -0.49 -0.46 -0.33 -0.26 0.37 0.51 0.90 2.37 2.42 2.75 2.77 2.95
0.5 of the way from R_2 to Γ: -0.87 -0.86 -0.80 -0.71 -0.59 -0.56 -0.44 -0.24 0.12 0.18 0.23 2.01 2.08 2.21 2.62 2.65
0.5 of the way from Γ to T_2: -0.74 -0.65 -0.58 -0.40 -0.33 -0.28 -0.26 -0.03 0.35 0.35 0.55 2.37 2.51 2.53 2.59 2.64
0.5 of the way from U_2 to Γ: -0.84 -0.80 -0.76 -0.76 -0.67 -0.59 -0.54 -0.49 0.17 0.22 0.26 2.39 2.42 2.60 2.63 2.79
0.5 of the way from Γ to V_2: -0.87 -0.85 -0.81 -0.70 -0.57 -0.55 -0.43 -0.24 0.12 0.19 0.21 2.01 2.09 2.19 2.63 2.65
The density of states per eV and atom, smeared by 0.1 eV, against the energy in eV from the Fermi level. An orbital's share counts only what lies in the atoms' spheres. Energies with no states are left out. Columns: total, N s, N p, Se p, Yb d, Yb f, Pb s, Pb p, up, down.
-8.0: 0.31 0.01 0.01 0.01 0.00 0.00 0.16 0.00 0.15 0.15
-7.8: 0.28 0.01 0.03 0.01 0.00 0.00 0.14 0.00 0.14 0.14
-7.6: 0.56 0.01 0.26 0.01 0.00 0.00 0.11 0.00 0.28 0.28
-7.4: 1.05 0.01 0.68 0.00 0.00 0.00 0.05 0.00 0.52 0.53
-7.2: 1.27 0.01 0.88 0.00 0.00 0.00 0.03 0.00 0.64 0.64
-7.0: 1.01 0.00 0.73 0.00 0.00 0.00 0.02 0.00 0.51 0.51
-6.8: 0.11 0.00 0.07 0.00 0.00 0.00 0.01 0.00 0.05 0.05
-6.6: 0.01 0.00 0.01 0.00 0.00 0.00 0.00 0.00 0.01 0.00
-6.4: 0.08 0.00 0.06 0.00 0.00 0.00 0.00 0.00 0.04 0.04
-6.2: 0.26 0.02 0.18 0.00 0.00 0.00 0.00 0.00 0.13 0.13
-6.0: 0.65 0.05 0.47 0.00 0.00 0.00 0.00 0.00 0.33 0.33
-5.8: 0.76 0.06 0.55 0.00 0.00 0.00 0.00 0.00 0.38 0.38
-5.6: 0.06 0.00 0.04 0.00 0.00 0.00 0.00 0.00 0.03 0.03
-5.2: 0.01 0.00 0.00 0.00 0.00 0.00 0.00 0.00 0.00 0.00
-5.0: 0.02 0.00 0.00 0.01 0.00 0.00 0.00 0.00 0.01 0.01
-4.8: 0.03 0.00 0.00 0.01 0.00 0.00 0.00 0.00 0.02 0.01
-4.6: 0.08 0.00 0.01 0.02 0.00 0.00 0.00 0.01 0.04 0.04
-4.4: 0.09 0.00 0.01 0.02 0.00 0.00 0.00 0.01 0.04 0.04
-4.2: 0.16 0.00 0.02 0.03 0.00 0.00 0.00 0.01 0.08 0.07
-4.0: 0.30 0.00 0.03 0.06 0.01 0.00 0.00 0.02 0.16 0.15
-3.8: 0.27 0.00 0.03 0.05 0.01 0.01 0.00 0.01 0.14 0.13
-3.6: 0.30 0.00 0.04 0.05 0.01 0.02 0.00 0.01 0.16 0.14
-3.4: 0.49 0.00 0.07 0.09 0.01 0.06 0.00 0.03 0.28 0.21
-3.2: 0.78 0.00 0.09 0.07 0.02 0.35 0.00 0.02 0.47 0.31
-3.0: 0.83 0.00 0.08 0.09 0.02 0.37 0.01 0.02 0.50 0.33
-2.8: 0.55 0.00 0.09 0.08 0.02 0.12 0.01 0.02 0.30 0.25
-2.6: 0.65 0.00 0.14 0.06 0.03 0.14 0.01 0.02 0.36 0.29
-2.4: 0.99 0.00 0.19 0.09 0.03 0.33 0.01 0.03 0.55 0.45
-2.2: 1.59 0.00 0.22 0.11 0.04 0.85 0.01 0.02 0.87 0.72
-2.0: 2.50 0.00 0.16 0.10 0.03 1.89 0.01 0.02 1.28 1.22
-1.8: 3.09 0.00 0.13 0.10 0.03 2.53 0.01 0.02 1.88 1.21
-1.6: 1.63 0.00 0.14 0.08 0.03 1.12 0.01 0.02 1.00 0.63
-1.4: 1.13 0.00 0.15 0.08 0.03 0.62 0.01 0.01 0.59 0.55
-1.2: 1.14 0.00 0.15 0.07 0.02 0.66 0.01 0.01 0.48 0.66
-1.0: 1.66 0.00 0.13 0.09 0.02 1.17 0.02 0.01 0.59 1.07
-0.8: 1.33 0.00 0.13 0.08 0.02 0.89 0.02 0.01 0.46 0.88
-0.6: 0.82 0.00 0.13 0.07 0.02 0.40 0.02 0.01 0.31 0.51
-0.4: 0.55 0.00 0.11 0.06 0.02 0.20 0.02 0.01 0.22 0.33
-0.2: 0.26 0.00 0.05 0.03 0.01 0.09 0.01 0.00 0.09 0.17
0.0: 0.33 0.00 0.02 0.01 0.00 0.25 0.01 0.00 0.11 0.22
0.2: 0.47 0.00 0.03 0.01 0.01 0.37 0.00 0.00 0.12 0.36
0.4: 0.16 0.00 0.02 0.00 0.00 0.11 0.00 0.00 0.02 0.13
0.6: 0.03 0.00 0.01 0.00 0.00 0.02 0.00 0.00 0.00 0.03
0.8: 0.01 0.00 0.00 0.00 0.00 0.00 0.00 0.00 0.00 0.01
1.0: 0.03 0.00 0.00 0.00 0.00 0.00 0.00 0.01 0.01 0.02
1.2: 0.04 0.00 0.00 0.00 0.00 0.00 0.00 0.01 0.02 0.02
1.4: 0.09 0.00 0.01 0.00 0.01 0.00 0.00 0.02 0.05 0.04
1.6: 0.08 0.00 0.00 0.00 0.00 0.00 0.00 0.02 0.04 0.05
1.8: 0.07 0.00 0.00 0.00 0.00 0.00 0.00 0.02 0.03 0.04
2.0: 0.08 0.00 0.01 0.00 0.00 0.00 0.00 0.02 0.04 0.04
2.2: 0.20 0.00 0.02 0.01 0.01 0.00 0.00 0.05 0.10 0.10
2.4: 0.45 0.00 0.11 0.01 0.02 0.00 0.00 0.06 0.23 0.22
2.6: 0.80 0.00 0.33 0.01 0.02 0.00 0.01 0.05 0.40 0.40
2.8: 0.94 0.00 0.41 0.01 0.03 0.00 0.01 0.05 0.47 0.47
3.0: 0.73 0.00 0.32 0.01 0.03 0.00 0.00 0.04 0.37 0.37
3.2: 0.89 0.00 0.41 0.02 0.04 0.00 0.00 0.04 0.45 0.44
3.4: 0.84 0.00 0.40 0.02 0.03 0.00 0.00 0.04 0.42 0.42
3.6: 0.53 0.00 0.19 0.01 0.04 0.00 0.00 0.05 0.27 0.26
3.8: 0.37 0.00 0.06 0.01 0.05 0.00 0.00 0.06 0.18 0.18
4.0: 0.36 0.00 0.05 0.02 0.05 0.00 0.00 0.05 0.19 0.17
4.2: 0.45 0.01 0.05 0.03 0.06 0.00 0.01 0.07 0.22 0.23
4.4: 0.43 0.01 0.04 0.03 0.06 0.00 0.01 0.07 0.21 0.22
4.6: 0.32 0.00 0.02 0.03 0.05 0.00 0.00 0.04 0.16 0.16
4.8: 0.36 0.00 0.03 0.03 0.06 0.00 0.00 0.04 0.19 0.18
5.0: 0.39 0.00 0.03 0.03 0.07 0.00 0.00 0.04 0.20 0.19
5.2: 0.44 0.00 0.03 0.03 0.08 0.00 0.00 0.05 0.23 0.22
5.4: 0.50 0.01 0.03 0.04 0.10 0.00 0.00 0.06 0.25 0.25
5.6: 0.37 0.00 0.02 0.02 0.08 0.00 0.00 0.04 0.18 0.19
5.8: 0.39 0.00 0.02 0.02 0.10 0.00 0.00 0.03 0.20 0.19
6.0: 0.40 0.01 0.02 0.02 0.09 0.00 0.00 0.03 0.19 0.20
6.2: 0.52 0.01 0.03 0.02 0.12 0.00 0.00 0.04 0.27 0.26
6.4: 0.52 0.01 0.03 0.01 0.12 0.00 0.00 0.03 0.26 0.26
6.6: 0.50 0.01 0.03 0.01 0.12 0.00 0.00 0.03 0.26 0.24

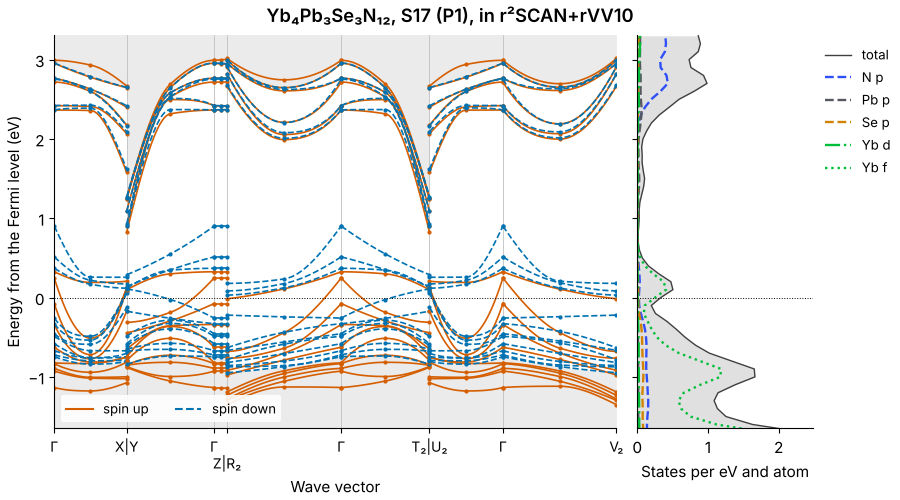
Bands and density of states of S17, in its cell of 22 atoms. It is a metal. Dots are calculated levels and lines join them in order of energy; only 16 bands round the Fermi level were kept for each spin, and any others lie in the grey areas.

S21, an ordered state, has 44 atoms in the cell that was calculated.
Its relaxation, from the learned potential's structure, with the volume in Å³/atom, the pressure in GPa, the largest force in eV/Å and the energy in meV/atom above the last step's:
21.939 +0.49 0.304 +2.15
21.939 +0.41 0.353 +1.34
22.275 +0.12 0.354 +1.46
21.634 +0.59 0.350 +0.94
21.328 +0.82 0.246 +1.06
21.593 +0.29 0.251 +0.19
21.947 -0.19 0.216 +0.60
22.062 -0.27 0.170 +1.21
21.593 +0.33 0.187 -0.19
21.926 +0.04 0.197 -0.22
22.249 -0.10 0.162 -0.10
22.554 -0.12 0.152 +0.21
21.926 +0.03 0.254 +0.32
21.593 +0.31 0.249 +0.23
21.422 +0.34 0.133 -0.23
21.799 -0.05 0.153 -0.28
22.124 -0.28 0.171 +0.09
21.877 -0.03 0.113 -0.44
21.877 0.00 0.114 -0.15
21.541 +0.26 0.098 -0.08
22.219 -0.32 0.081 -0.09
22.188 -0.23 0.131 0.00
The relaxation didn't finish. Its last structure:
P1; a 6.111, b 6.113, c 26.493, α 93.2, β 96.4, γ 101.0
Yb 0.309 0.879 0.901
Yb 0.170 0.703 0.096
Yb 0.785 0.865 0.858
Yb 0.196 0.219 0.144
Yb 0.809 0.379 0.902
Yb 0.670 0.204 0.097
Yb 0.285 0.363 0.857
Yb 0.696 0.720 0.143
Pb 0.611 0.662 0.997
Pb 0.485 0.081 0.765
Pb 0.996 0.506 0.234
Pb 0.112 0.162 0.998
Pb 0.984 0.581 0.765
Pb 0.493 0.999 0.233
Se 0.480 0.592 0.772
Se 0.513 0.481 0.231
Se 0.608 0.157 0.988
Se 0.996 0.078 0.772
Se 0.974 0.021 0.232
Se 0.104 0.662 0.987
N 0.973 0.693 0.445
N 0.512 0.807 0.524
N 0.421 0.455 0.101
N 0.560 0.630 0.905
N 0.143 0.812 0.651
N 0.353 0.759 0.352
N 0.441 0.683 0.383
N 0.043 0.785 0.614
N 0.946 0.473 0.141
N 0.536 0.115 0.854
N 0.524 0.783 0.564
N 0.989 0.818 0.477
N 0.403 0.211 0.441
N 0.065 0.338 0.532
N 0.924 0.956 0.100
N 0.061 0.130 0.905
N 0.643 0.362 0.646
N 0.895 0.287 0.354
N 0.857 0.160 0.382
N 0.486 0.287 0.622
N 0.442 0.967 0.141
N 0.031 0.612 0.855
N 0.961 0.258 0.559
N 0.519 0.295 0.474
Yb has 4 N at 2.24–2.37 Å; Pb has 1 N at 2.34–2.43 Å; N–N contacts of 1.10 Å.
By those neighbours, the Yb polyhedra share corners and edges with one another and form sheets; no two Pb share an anion; no two Se share an anion. All the bonds between cations and anions together form isolated groups and sheets.

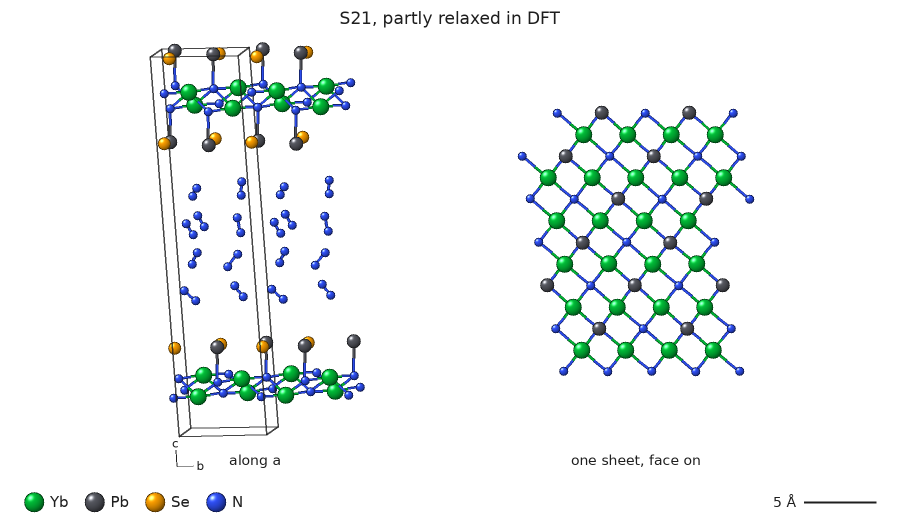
S21, partly relaxed in DFT, seen along a (left) and as one sheet, face on (right), with its conventional cell outlined.

Volume 21.88 Å³/atom. Energy +6.5 meV/atom above DFT's lowest, where the learned potential had +1.5 above its own lowest of these.
On the final k-mesh, 4×4×1, the largest force is 0.120 eV/Å.
It is a metal, with 0.315 states per eV and atom at the Fermi level (0.027 up and 0.288 down), whose weight in the atoms' spheres is 79% Yb f, 10% N p and 5% Se p.
The net moment's size is 7.69 μB for the 44 atoms, with N 0.00 to 0.22 and Yb 0.72 to 0.76 in the atoms' spheres.
The relaxation and the bands in r²SCAN+rVV10 took 34644 s on 60 CPU cores (Intel(R) Xeon(R) Processor), not counting earlier runs of it.
The density of states per eV and atom, smeared by 0.1 eV, against the energy in eV from the Fermi level. An orbital's share counts only what lies in the atoms' spheres. Energies with no states are left out. Columns: total, N s, N p, Se p, Yb d, Yb f, Pb s, Pb p, up, down.
-8.0: 0.24 0.01 0.01 0.01 0.00 0.00 0.12 0.00 0.12 0.12
-7.8: 0.56 0.01 0.18 0.01 0.00 0.00 0.17 0.00 0.28 0.28
-7.6: 1.02 0.01 0.58 0.01 0.00 0.00 0.11 0.00 0.51 0.51
-7.4: 1.33 0.01 0.87 0.00 0.00 0.00 0.08 0.00 0.66 0.67
-7.2: 1.25 0.01 0.86 0.00 0.00 0.00 0.06 0.00 0.63 0.63
-7.0: 0.25 0.00 0.17 0.00 0.00 0.00 0.01 0.00 0.12 0.12
-6.8: 0.02 0.00 0.01 0.00 0.00 0.00 0.00 0.00 0.01 0.01
-6.6: 0.06 0.00 0.04 0.00 0.00 0.00 0.00 0.00 0.03 0.03
-6.4: 0.18 0.01 0.13 0.00 0.00 0.00 0.00 0.00 0.09 0.09
-6.2: 0.60 0.04 0.43 0.00 0.00 0.00 0.00 0.00 0.30 0.30
-6.0: 0.78 0.06 0.56 0.00 0.00 0.00 0.00 0.00 0.39 0.39
-5.8: 0.19 0.02 0.14 0.00 0.00 0.00 0.00 0.00 0.10 0.10
-5.2: 0.01 0.00 0.00 0.00 0.00 0.00 0.00 0.00 0.00 0.00
-5.0: 0.01 0.00 0.00 0.00 0.00 0.00 0.00 0.00 0.01 0.01
-4.8: 0.05 0.00 0.00 0.01 0.00 0.00 0.00 0.00 0.03 0.02
-4.6: 0.03 0.00 0.00 0.01 0.00 0.00 0.00 0.00 0.02 0.02
-4.4: 0.06 0.00 0.00 0.01 0.00 0.00 0.00 0.01 0.04 0.02
-4.2: 0.14 0.00 0.01 0.03 0.00 0.00 0.00 0.01 0.07 0.06
-4.0: 0.27 0.00 0.03 0.05 0.01 0.00 0.00 0.02 0.15 0.12
-3.8: 0.25 0.00 0.04 0.05 0.01 0.01 0.00 0.01 0.13 0.12
-3.6: 0.34 0.00 0.04 0.07 0.01 0.02 0.00 0.02 0.19 0.15
-3.4: 0.41 0.00 0.05 0.07 0.01 0.06 0.00 0.02 0.24 0.17
-3.2: 0.71 0.00 0.08 0.08 0.01 0.27 0.00 0.02 0.52 0.19
-3.0: 0.90 0.00 0.09 0.09 0.02 0.41 0.01 0.03 0.64 0.26
-2.8: 0.53 0.00 0.08 0.07 0.02 0.13 0.00 0.02 0.33 0.21
-2.6: 0.64 0.00 0.13 0.07 0.02 0.13 0.01 0.03 0.37 0.27
-2.4: 0.88 0.00 0.17 0.08 0.03 0.27 0.01 0.03 0.51 0.37
-2.2: 1.31 0.00 0.20 0.09 0.03 0.64 0.01 0.02 0.83 0.48
-2.0: 2.50 0.00 0.17 0.10 0.03 1.86 0.01 0.02 1.68 0.82
-1.8: 3.38 0.00 0.14 0.10 0.03 2.80 0.01 0.02 2.26 1.12
-1.6: 1.90 0.00 0.16 0.10 0.03 1.31 0.01 0.02 0.98 0.92
-1.4: 1.10 0.00 0.15 0.07 0.03 0.60 0.01 0.02 0.46 0.65
-1.2: 1.04 0.00 0.16 0.08 0.03 0.50 0.02 0.02 0.42 0.61
-1.0: 1.53 0.00 0.13 0.08 0.02 1.07 0.02 0.01 0.33 1.20
-0.8: 1.51 0.00 0.13 0.08 0.02 1.05 0.02 0.01 0.30 1.21
-0.6: 0.86 0.00 0.14 0.08 0.02 0.39 0.02 0.01 0.29 0.57
-0.4: 0.57 0.00 0.12 0.07 0.02 0.19 0.02 0.01 0.21 0.36
-0.2: 0.32 0.00 0.07 0.04 0.01 0.11 0.01 0.00 0.10 0.22
0.0: 0.28 0.00 0.02 0.01 0.00 0.21 0.00 0.00 0.01 0.26
0.2: 0.44 0.00 0.03 0.01 0.00 0.35 0.00 0.00 0.01 0.43
0.4: 0.20 0.00 0.02 0.00 0.00 0.14 0.00 0.00 0.00 0.20
0.6: 0.05 0.00 0.01 0.00 0.00 0.03 0.00 0.00 0.00 0.05
0.8: 0.03 0.00 0.01 0.00 0.00 0.02 0.00 0.00 0.00 0.03
1.0: 0.02 0.00 0.00 0.00 0.00 0.00 0.00 0.00 0.01 0.01
1.2: 0.04 0.00 0.00 0.00 0.00 0.00 0.00 0.01 0.02 0.02
1.4: 0.12 0.00 0.01 0.00 0.01 0.00 0.00 0.03 0.06 0.06
1.6: 0.09 0.00 0.01 0.00 0.00 0.00 0.00 0.03 0.04 0.05
1.8: 0.02 0.00 0.00 0.00 0.00 0.00 0.00 0.01 0.01 0.01
2.0: 0.09 0.00 0.01 0.00 0.00 0.00 0.00 0.03 0.05 0.04
2.2: 0.23 0.00 0.06 0.00 0.01 0.00 0.00 0.03 0.12 0.11
2.4: 0.58 0.00 0.23 0.01 0.01 0.00 0.00 0.04 0.29 0.29
2.6: 0.87 0.00 0.39 0.01 0.02 0.00 0.00 0.04 0.45 0.43
2.8: 1.01 0.00 0.43 0.02 0.03 0.00 0.00 0.06 0.50 0.51
3.0: 1.03 0.00 0.47 0.02 0.03 0.00 0.00 0.05 0.51 0.51
3.2: 0.85 0.00 0.41 0.01 0.03 0.00 0.00 0.04 0.43 0.43
3.4: 0.54 0.00 0.19 0.01 0.04 0.00 0.00 0.04 0.28 0.26
3.6: 0.42 0.00 0.05 0.02 0.05 0.00 0.01 0.07 0.21 0.21
3.8: 0.44 0.01 0.04 0.02 0.05 0.00 0.01 0.08 0.22 0.22
4.0: 0.29 0.00 0.04 0.01 0.03 0.00 0.00 0.04 0.14 0.15
4.2: 0.35 0.01 0.04 0.02 0.05 0.00 0.01 0.05 0.19 0.17
4.4: 0.34 0.01 0.03 0.02 0.04 0.00 0.01 0.05 0.17 0.18
4.6: 0.30 0.00 0.02 0.02 0.05 0.00 0.00 0.04 0.15 0.16
4.8: 0.39 0.00 0.02 0.04 0.06 0.00 0.00 0.06 0.21 0.18
5.0: 0.44 0.00 0.03 0.03 0.08 0.00 0.00 0.05 0.22 0.22
5.2: 0.51 0.00 0.03 0.03 0.10 0.00 0.01 0.05 0.26 0.25
5.4: 0.45 0.00 0.03 0.02 0.10 0.00 0.00 0.04 0.22 0.23
5.6: 0.47 0.00 0.03 0.02 0.10 0.00 0.00 0.04 0.23 0.24
5.8: 0.38 0.00 0.02 0.02 0.08 0.00 0.00 0.03 0.18 0.19
6.0: 0.43 0.01 0.02 0.02 0.09 0.00 0.00 0.04 0.22 0.21
6.2: 0.50 0.01 0.03 0.02 0.11 0.00 0.00 0.04 0.26 0.25
6.4: 0.38 0.01 0.02 0.01 0.09 0.00 0.00 0.03 0.18 0.20
6.6: 0.42 0.01 0.02 0.02 0.10 0.00 0.00 0.04 0.22 0.20
6.8: 0.60 0.01 0.04 0.02 0.16 0.00 0.00 0.04 0.32 0.28
7.0: 0.60 0.01 0.04 0.01 0.17 0.00 0.00 0.03 0.29 0.31
7.2: 0.55 0.01 0.04 0.01 0.14 0.00 0.00 0.02 0.27 0.27
7.4: 0.55 0.01 0.03 0.01 0.14 0.00 0.00 0.02 0.28 0.27
7.6: 0.56 0.01 0.04 0.01 0.14 0.00 0.00 0.02 0.28 0.28
7.8: 0.59 0.01 0.04 0.01 0.15 0.00 0.00 0.02 0.30 0.29

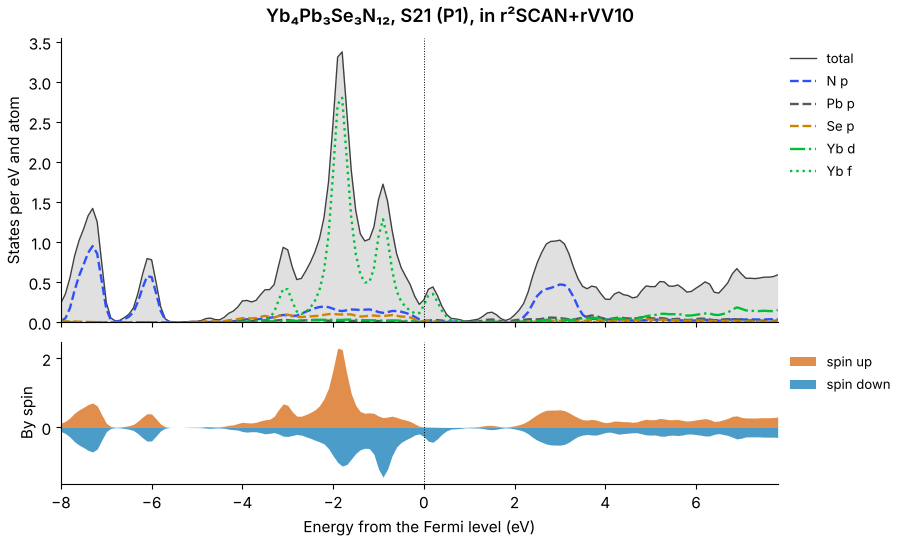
Density of states of S21, smeared by 0.1 eV. It is a metal. No bands along a path were calculated for this cell of 44 atoms.

S25, an ordered state, has 22 atoms in the cell that was calculated.
Its relaxation, from the learned potential's structure, with the volume in Å³/atom, the pressure in GPa, the largest force in eV/Å and the energy in meV/atom above the last step's:
22.053 +0.40 0.269 +1.04
22.053 +0.43 0.237 +1.68
22.496 +0.06 0.344 +1.91
21.623 +0.71 0.185 +0.44
21.623 +0.74 0.190 +0.27
22.058 +0.34 0.272 -0.16
22.249 -0.38 0.207 -1.09
22.122 -0.57 0.209 -0.24
21.999 -0.27 0.152 -1.01
21.763 +0.60 0.223 0.00
The relaxation didn't finish. Its last structure:
P1; a 3.918, b 4.701, c 26.381, α 85.1, β 88.7, γ 89.9
Yb 0.531 0.647 0.144
Yb 0.057 0.790 0.857
Yb 0.037 0.170 0.097
Yb 0.551 0.269 0.900
Pb 0.508 0.104 0.235
Pb 0.533 0.724 0.995
Pb 0.074 0.334 0.764
Se 0.012 0.623 0.233
Se 0.037 0.229 0.987
Se 0.572 0.830 0.772
N 0.025 0.231 0.563
N 0.994 0.300 0.383
N 0.550 0.770 0.904
N 0.037 0.666 0.102
N 0.983 0.058 0.538
N 0.491 0.696 0.626
N 0.559 0.504 0.650
N 0.486 0.807 0.448
N 0.059 0.293 0.854
N 0.530 0.152 0.142
N 0.012 0.136 0.356
N 0.505 0.611 0.474
Yb has 4 N at 2.24–2.37 Å; Pb has 1 N at 2.36–2.44 Å; N–N contacts of 1.10 Å.
By those neighbours, the Yb polyhedra share corners and edges with one another and form sheets; no two Pb share an anion; no two Se share an anion. All the bonds between cations and anions together form isolated groups and sheets.

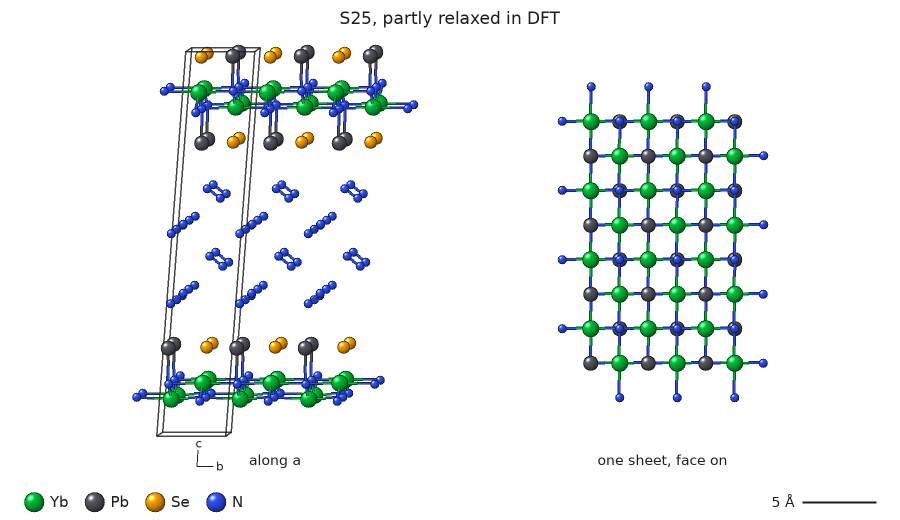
S25, partly relaxed in DFT, seen along a (left) and as one sheet, face on (right), with its conventional cell outlined.

Volume 22.00 Å³/atom. Energy +7.5 meV/atom above DFT's lowest, where the learned potential had +1.6 above its own lowest of these.
On the final k-mesh, 9×7×2, the largest force is 0.146 eV/Å.
It is a metal, with 0.346 states per eV and atom at the Fermi level (0.106 up and 0.240 down), whose weight in the atoms' spheres is 80% Yb f, 9% N p and 5% Se p.
The net moment's size is 1.99 μB for the 22 atoms, with N 0.00 to 0.22 and Yb -0.73 to 0.76 in the atoms' spheres.
The relaxation and the bands in r²SCAN+rVV10 took 40656 s on 16 CPU cores (AMD EPYC), not counting earlier runs of it.
The bands nearest the Fermi level, in eV from it, for the up spin:
Γ: -1.09 -0.99 -0.90 -0.88 -0.72 -0.55 -0.23 -0.05 0.22 0.25 1.94 2.42 2.75 2.92 2.99 3.19
X: -1.09 -1.07 -0.95 -0.86 -0.72 -0.57 -0.20 0.08 0.12 0.30 1.57 2.03 2.13 2.65 2.80 2.96
Y: -0.99 -0.91 -0.85 -0.82 -0.76 -0.68 -0.63 -0.47 -0.36 0.19 0.92 1.00 1.14 1.25 1.33 1.36
Z: -1.09 -0.99 -0.90 -0.88 -0.72 -0.55 -0.23 -0.05 0.22 0.25 1.94 2.42 2.72 2.92 3.03 3.19
R_2: -1.32 -1.29 -1.27 -1.22 -0.96 -0.96 -0.93 -0.89 -0.64 0.03 2.35 2.48 2.53 2.60 2.90 3.03
T_2: -0.99 -0.91 -0.85 -0.82 -0.76 -0.68 -0.63 -0.47 -0.36 0.19 0.92 1.00 1.14 1.25 1.33 1.36
U_2: -1.09 -1.07 -0.95 -0.86 -0.72 -0.57 -0.20 0.08 0.12 0.30 1.57 2.03 2.13 2.65 2.78 2.96
V_2: -1.32 -1.29 -1.27 -1.22 -0.96 -0.96 -0.93 -0.89 -0.64 0.03 2.35 2.48 2.53 2.60 2.90 3.03
0.5 of the way from Γ to X: -1.19 -1.17 -1.04 -0.96 -0.84 -0.75 -0.72 -0.60 -0.45 0.15 2.24 2.50 2.69 2.90 2.95 3.11
0.5 of the way from Y to Γ: -1.05 -0.91 -0.87 -0.77 -0.51 -0.32 -0.29 -0.27 -0.21 0.32 2.11 2.31 2.39 2.54 2.59 2.68
0.5 of the way from Γ to Z: -1.09 -0.99 -0.90 -0.88 -0.72 -0.55 -0.23 -0.05 0.22 0.25 1.94 2.42 2.73 2.92 3.01 3.19
0.5 of the way from R_2 to Γ: -1.21 -1.05 -0.96 -0.89 -0.85 -0.77 -0.66 -0.60 -0.57 0.18 2.02 2.10 2.20 2.42 2.60 2.72
0.5 of the way from Γ to T_2: -1.05 -0.91 -0.87 -0.77 -0.51 -0.32 -0.29 -0.27 -0.21 0.32 2.11 2.31 2.40 2.54 2.59 2.67
0.5 of the way from U_2 to Γ: -1.19 -1.17 -1.04 -0.96 -0.84 -0.75 -0.72 -0.60 -0.45 0.15 2.24 2.50 2.68 2.92 2.95 3.10
0.5 of the way from Γ to V_2: -1.18 -1.03 -0.96 -0.89 -0.85 -0.77 -0.65 -0.58 -0.56 0.18 2.02 2.09 2.21 2.44 2.60 2.67
The bands nearest the Fermi level, in eV from it, for the down spin:
Γ: -0.72 -0.66 -0.61 -0.59 -0.53 -0.48 -0.28 -0.22 0.19 0.50 1.06 1.94 2.42 2.77 2.92 3.01
X: -0.79 -0.76 -0.73 -0.71 -0.54 -0.15 0.04 0.09 0.10 0.15 0.36 1.60 2.06 2.12 2.67 2.80
Y: -0.85 -0.69 -0.64 -0.62 -0.60 -0.49 -0.27 0.03 0.11 0.29 0.31 0.96 1.04 1.14 1.34 1.37
Z: -0.72 -0.66 -0.61 -0.59 -0.53 -0.48 -0.28 -0.22 0.19 0.50 1.06 1.94 2.42 2.75 2.92 3.03
R_2: -0.91 -0.90 -0.87 -0.84 -0.78 -0.72 -0.67 -0.25 0.01 0.08 0.29 2.35 2.48 2.53 2.60 2.94
T_2: -0.85 -0.69 -0.64 -0.62 -0.60 -0.49 -0.27 0.03 0.11 0.29 0.31 0.96 1.04 1.14 1.34 1.37
U_2: -0.79 -0.76 -0.73 -0.71 -0.54 -0.15 0.04 0.09 0.10 0.15 0.36 1.60 2.06 2.12 2.67 2.78
V_2: -0.91 -0.90 -0.87 -0.84 -0.78 -0.72 -0.67 -0.25 0.01 0.08 0.29 2.35 2.48 2.53 2.60 2.94
0.5 of the way from Γ to X: -0.85 -0.81 -0.79 -0.75 -0.68 -0.54 -0.50 -0.43 0.10 0.18 0.38 2.24 2.52 2.71 2.92 2.97
0.5 of the way from Y to Γ: -0.78 -0.68 -0.54 -0.44 -0.38 -0.30 -0.15 -0.04 0.24 0.33 0.68 2.11 2.35 2.40 2.54 2.59
0.5 of the way from Γ to Z: -0.72 -0.66 -0.61 -0.59 -0.53 -0.48 -0.28 -0.22 0.19 0.50 1.06 1.94 2.42 2.76 2.92 3.02
0.5 of the way from R_2 to Γ: -0.86 -0.82 -0.79 -0.76 -0.65 -0.59 -0.43 -0.26 0.12 0.17 0.32 2.04 2.11 2.19 2.42 2.61
0.5 of the way from Γ to T_2: -0.78 -0.68 -0.54 -0.44 -0.38 -0.30 -0.15 -0.04 0.24 0.33 0.68 2.11 2.35 2.40 2.54 2.59
0.5 of the way from U_2 to Γ: -0.85 -0.81 -0.79 -0.75 -0.68 -0.54 -0.50 -0.43 0.10 0.18 0.38 2.24 2.52 2.71 2.93 2.98
0.5 of the way from Γ to V_2: -0.86 -0.83 -0.79 -0.72 -0.58 -0.54 -0.40 -0.23 0.09 0.12 0.29 2.04 2.11 2.20 2.44 2.60
The density of states per eV and atom, smeared by 0.1 eV, against the energy in eV from the Fermi level. An orbital's share counts only what lies in the atoms' spheres. Energies with no states are left out. Columns: total, N s, N p, Se p, Yb d, Yb f, Pb s, Pb p, up, down.
-8.0: 0.29 0.01 0.02 0.01 0.00 0.00 0.15 0.00 0.14 0.14
-7.8: 0.39 0.01 0.08 0.01 0.00 0.00 0.15 0.00 0.19 0.20
-7.6: 0.89 0.01 0.48 0.01 0.00 0.00 0.12 0.00 0.45 0.45
-7.4: 1.41 0.01 0.91 0.00 0.00 0.00 0.08 0.00 0.70 0.70
-7.2: 1.40 0.01 0.98 0.00 0.00 0.00 0.04 0.00 0.70 0.70
-7.0: 0.27 0.00 0.18 0.00 0.00 0.00 0.02 0.00 0.14 0.14
-6.8: 0.01 0.00 0.00 0.00 0.00 0.00 0.00 0.00 0.01 0.01
-6.6: 0.04 0.00 0.03 0.00 0.00 0.00 0.00 0.00 0.02 0.02
-6.4: 0.14 0.01 0.10 0.00 0.00 0.00 0.00 0.00 0.07 0.07
-6.2: 0.55 0.04 0.40 0.00 0.00 0.00 0.00 0.00 0.28 0.28
-6.0: 0.80 0.06 0.58 0.00 0.00 0.00 0.00 0.00 0.40 0.40
-5.8: 0.26 0.02 0.19 0.00 0.00 0.00 0.00 0.00 0.13 0.13
-5.6: 0.02 0.00 0.01 0.00 0.00 0.00 0.00 0.00 0.01 0.01
-5.0: 0.02 0.00 0.00 0.00 0.00 0.00 0.00 0.00 0.01 0.01
-4.8: 0.02 0.00 0.00 0.00 0.00 0.00 0.00 0.00 0.01 0.01
-4.6: 0.06 0.00 0.00 0.01 0.00 0.00 0.00 0.01 0.03 0.03
-4.4: 0.09 0.00 0.01 0.02 0.00 0.00 0.00 0.01 0.04 0.04
-4.2: 0.10 0.00 0.01 0.02 0.00 0.00 0.00 0.01 0.06 0.05
-4.0: 0.27 0.00 0.03 0.06 0.00 0.00 0.00 0.02 0.14 0.13
-3.8: 0.30 0.00 0.04 0.06 0.01 0.01 0.00 0.02 0.15 0.15
-3.6: 0.26 0.00 0.04 0.05 0.01 0.01 0.00 0.01 0.14 0.12
-3.4: 0.43 0.00 0.06 0.07 0.01 0.06 0.00 0.02 0.25 0.18
-3.2: 0.80 0.00 0.08 0.08 0.01 0.34 0.00 0.03 0.47 0.33
-3.0: 0.85 0.00 0.09 0.09 0.02 0.38 0.01 0.02 0.51 0.34
-2.8: 0.56 0.00 0.09 0.08 0.02 0.12 0.01 0.02 0.31 0.25
-2.6: 0.63 0.00 0.13 0.06 0.02 0.13 0.01 0.02 0.34 0.29
-2.4: 0.91 0.00 0.18 0.07 0.03 0.29 0.01 0.03 0.50 0.41
-2.2: 1.50 0.00 0.20 0.10 0.03 0.80 0.01 0.02 0.84 0.66
-2.0: 2.62 0.00 0.16 0.10 0.03 2.01 0.01 0.02 1.42 1.20
-1.8: 3.17 0.00 0.14 0.10 0.03 2.59 0.01 0.02 1.94 1.23
-1.6: 1.77 0.00 0.16 0.09 0.03 1.18 0.01 0.02 0.95 0.82
-1.4: 1.14 0.00 0.16 0.08 0.03 0.60 0.01 0.02 0.55 0.59
-1.2: 1.13 0.00 0.16 0.08 0.02 0.60 0.01 0.02 0.52 0.61
-1.0: 1.59 0.00 0.12 0.08 0.02 1.13 0.02 0.01 0.59 1.00
-0.8: 1.38 0.00 0.13 0.08 0.02 0.92 0.02 0.01 0.44 0.94
-0.6: 0.83 0.00 0.14 0.08 0.02 0.37 0.02 0.01 0.32 0.51
-0.4: 0.53 0.00 0.11 0.06 0.02 0.18 0.02 0.01 0.23 0.31
-0.2: 0.28 0.00 0.06 0.03 0.01 0.09 0.01 0.00 0.10 0.18
0.0: 0.33 0.00 0.02 0.01 0.00 0.25 0.00 0.00 0.10 0.23
0.2: 0.46 0.00 0.03 0.01 0.01 0.36 0.00 0.00 0.14 0.32
0.4: 0.16 0.00 0.02 0.00 0.00 0.11 0.00 0.00 0.02 0.13
0.6: 0.04 0.00 0.01 0.00 0.00 0.02 0.00 0.00 0.00 0.04
0.8: 0.02 0.00 0.00 0.00 0.00 0.01 0.00 0.00 0.00 0.02
1.0: 0.03 0.00 0.00 0.00 0.00 0.00 0.00 0.00 0.01 0.02
1.2: 0.03 0.00 0.00 0.00 0.00 0.00 0.00 0.01 0.02 0.02
1.4: 0.08 0.00 0.00 0.00 0.01 0.00 0.00 0.02 0.04 0.04
1.6: 0.10 0.00 0.01 0.00 0.01 0.00 0.00 0.03 0.05 0.05
1.8: 0.09 0.00 0.01 0.00 0.00 0.00 0.00 0.02 0.04 0.05
2.0: 0.11 0.00 0.03 0.00 0.00 0.00 0.00 0.01 0.06 0.06
2.2: 0.29 0.00 0.07 0.01 0.01 0.00 0.00 0.05 0.15 0.14
2.4: 0.61 0.00 0.21 0.01 0.02 0.00 0.00 0.05 0.30 0.30
2.6: 0.82 0.00 0.33 0.01 0.02 0.00 0.01 0.05 0.41 0.41
2.8: 0.78 0.00 0.31 0.02 0.03 0.00 0.00 0.05 0.39 0.39
3.0: 0.93 0.00 0.45 0.01 0.03 0.00 0.00 0.04 0.47 0.47
3.2: 1.03 0.00 0.51 0.01 0.04 0.00 0.00 0.04 0.52 0.51
3.4: 0.60 0.00 0.24 0.02 0.04 0.00 0.00 0.04 0.30 0.30
3.6: 0.39 0.00 0.08 0.01 0.04 0.00 0.00 0.06 0.20 0.19
3.8: 0.35 0.00 0.04 0.01 0.04 0.00 0.00 0.06 0.18 0.18
4.0: 0.41 0.01 0.05 0.02 0.05 0.00 0.01 0.06 0.21 0.20
4.2: 0.43 0.01 0.04 0.03 0.05 0.00 0.01 0.06 0.21 0.22
4.4: 0.40 0.00 0.03 0.03 0.06 0.00 0.01 0.06 0.19 0.21
4.6: 0.30 0.00 0.02 0.02 0.05 0.00 0.00 0.04 0.15 0.15
4.8: 0.36 0.00 0.02 0.03 0.06 0.00 0.00 0.04 0.18 0.18
5.0: 0.43 0.00 0.03 0.04 0.08 0.00 0.00 0.05 0.22 0.21
5.2: 0.50 0.00 0.03 0.03 0.10 0.00 0.01 0.05 0.25 0.25
5.4: 0.48 0.00 0.03 0.03 0.09 0.00 0.00 0.05 0.24 0.25
5.6: 0.40 0.00 0.02 0.02 0.09 0.00 0.00 0.04 0.20 0.20
5.8: 0.41 0.00 0.02 0.02 0.10 0.00 0.00 0.03 0.20 0.21
6.0: 0.45 0.00 0.03 0.02 0.10 0.00 0.00 0.04 0.23 0.22
6.2: 0.49 0.01 0.03 0.02 0.12 0.00 0.00 0.03 0.24 0.24
6.4: 0.41 0.01 0.02 0.01 0.11 0.00 0.00 0.03 0.20 0.21
6.6: 0.39 0.01 0.02 0.01 0.10 0.00 0.00 0.03 0.20 0.20

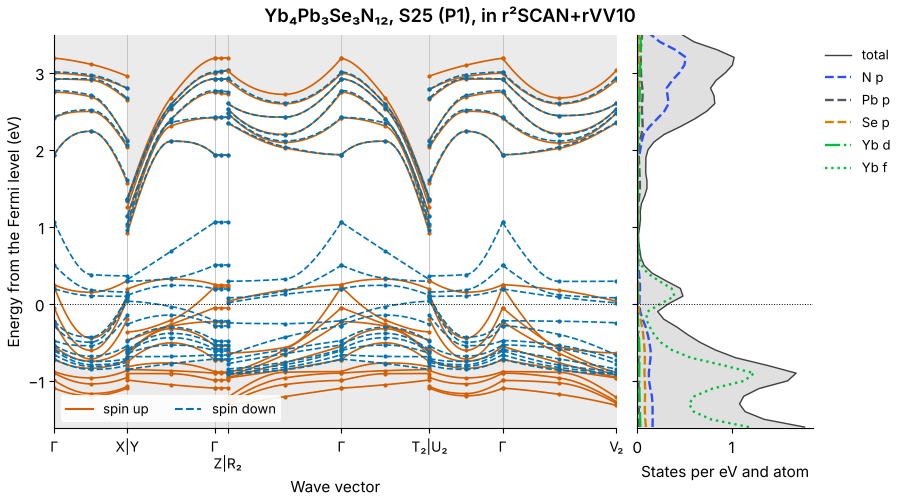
Bands and density of states of S25, in its cell of 22 atoms. It is a metal. Dots are calculated levels and lines join them in order of energy; only 16 bands round the Fermi level were kept for each spin, and any others lie in the grey areas.

S26, an ordered state, has 22 atoms in the cell that was calculated.
Its relaxation, from the learned potential's structure, with the volume in Å³/atom, the pressure in GPa, the largest force in eV/Å and the energy in meV/atom above the last step's:
21.840 +0.47 0.280 +2.03
22.279 +0.11 0.271 +2.18
21.415 +0.73 0.242 +2.13
21.840 +0.44 0.216 +2.55
22.279 +0.13 0.342 +2.64
22.307 -0.40 0.322 +1.63
22.512 -0.59 0.160 +1.51
22.512 -0.55 0.193 +1.30
22.063 -0.21 0.176 +0.75
21.633 +0.05 0.210 +0.83
21.218 +0.44 0.117 +0.56
21.286 +0.39 0.252 +0.55
21.218 +0.44 0.112 +0.80
21.644 -0.01 0.204 +0.31
22.099 -0.29 0.132 +0.23
21.799 -0.09 0.067 -0.05
21.384 +0.22 0.107 +0.15
21.643 -0.02 0.312 -0.09
21.781 +0.04 0.162 0.00
The relaxation didn't finish. Its last structure:
P1; a 3.904, b 4.705, c 25.923, α 90.5, β 90.3, γ 90.1
Yb 0.775 0.033 0.143
Yb 0.254 0.023 0.852
Yb 0.272 0.530 0.099
Yb 0.756 0.525 0.899
Pb 0.776 0.539 0.237
Pb 0.273 0.025 0.003
Pb 0.253 0.520 0.760
Se 0.753 0.003 0.763
Se 0.277 0.049 0.229
Se 0.771 0.524 0.010
N 0.654 0.226 0.621
N 0.156 0.854 0.371
N 0.755 0.026 0.894
N 0.274 0.027 0.095
N 0.626 0.192 0.455
N 0.123 0.872 0.538
N 0.275 0.677 0.541
N 0.776 0.386 0.449
N 0.255 0.520 0.854
N 0.775 0.536 0.146
N 0.305 0.671 0.357
N 0.811 0.404 0.636
Yb has 4 N at 2.24–2.37 Å; Pb has 1 N at 2.36–2.43 Å; N–N contacts of 1.10 Å.
By those neighbours, the Yb polyhedra share corners and edges with one another and form sheets; no two Pb share an anion; no two Se share an anion. All the bonds between cations and anions together form isolated groups and sheets.

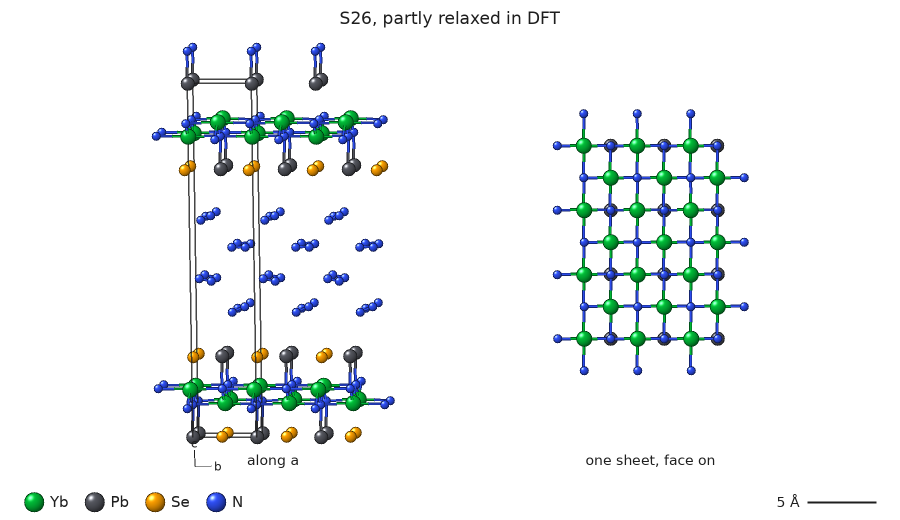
S26, partly relaxed in DFT, seen along a (left) and as one sheet, face on (right), with its conventional cell outlined.

Volume 21.64 Å³/atom. Energy +5.9 meV/atom above DFT's lowest, where the learned potential had +1.7 above its own lowest of these.
On the final k-mesh, 9×7×2, the largest force is 0.109 eV/Å.
It is a metal, with 0.343 states per eV and atom at the Fermi level (0.105 up and 0.237 down), whose weight in the atoms' spheres is 79% Yb f, 10% N p and 6% Se p.
The net moment's size is 1.99 μB for the 22 atoms, with N -0.02 to 0.23 and Yb -0.73 to 0.76 in the atoms' spheres.
The relaxation and the bands in r²SCAN+rVV10 took 34561 s on 16 CPU cores (AMD EPYC), not counting earlier runs of it.
The bands nearest the Fermi level, in eV from it, for the up spin:
Γ: -1.11 -1.07 -0.90 -0.87 -0.71 -0.54 -0.36 -0.27 0.23 0.45 2.13 2.41 2.66 2.75 2.87 2.89
X: -1.00 -0.96 -0.92 -0.82 -0.74 -0.72 -0.66 -0.44 -0.33 0.14 0.90 0.99 1.08 1.26 1.32 1.33
Y: -1.11 -1.07 -0.90 -0.87 -0.71 -0.54 -0.36 -0.27 0.23 0.45 2.13 2.41 2.66 2.75 2.84 2.93
Z: -1.06 -1.03 -1.02 -0.79 -0.71 -0.64 -0.14 0.01 0.18 0.28 1.62 2.06 2.14 2.64 2.72 2.83
R_2: -1.33 -1.32 -1.29 -1.21 -1.01 -0.94 -0.91 -0.88 -0.62 0.01 2.80 2.83 2.88 2.92 2.93 3.31
T_2: -1.06 -1.03 -1.02 -0.79 -0.71 -0.64 -0.14 0.01 0.18 0.28 1.62 2.06 2.14 2.64 2.73 2.84
U_2: -1.33 -1.32 -1.29 -1.21 -1.01 -0.94 -0.91 -0.88 -0.62 0.01 2.80 2.82 2.88 2.92 2.93 3.31
V_2: -1.00 -0.96 -0.92 -0.82 -0.74 -0.72 -0.66 -0.44 -0.33 0.14 0.90 0.99 1.08 1.26 1.32 1.33
0.5 of the way from Γ to X: -1.11 -1.05 -0.81 -0.71 -0.60 -0.46 -0.25 -0.20 -0.18 0.33 2.35 2.42 2.50 2.56 2.60 2.66
0.5 of the way from Y to Γ: -1.11 -1.07 -0.90 -0.87 -0.71 -0.54 -0.36 -0.27 0.23 0.45 2.13 2.41 2.66 2.75 2.85 2.92
0.5 of the way from Γ to Z: -1.24 -1.07 -1.04 -1.00 -0.87 -0.78 -0.71 -0.56 -0.52 0.17 2.39 2.54 2.57 2.66 2.79 2.94
0.5 of the way from R_2 to Γ: -1.16 -1.04 -0.98 -0.95 -0.86 -0.75 -0.70 -0.57 -0.48 0.14 2.04 2.09 2.17 2.65 2.69 2.82
0.5 of the way from Γ to T_2: -1.24 -1.07 -1.04 -1.00 -0.87 -0.78 -0.71 -0.56 -0.52 0.17 2.39 2.54 2.57 2.66 2.80 2.93
0.5 of the way from U_2 to Γ: -1.16 -1.04 -0.98 -0.95 -0.86 -0.75 -0.70 -0.57 -0.48 0.14 2.04 2.09 2.17 2.65 2.69 2.82
0.5 of the way from Γ to V_2: -1.11 -1.05 -0.81 -0.71 -0.60 -0.46 -0.25 -0.20 -0.18 0.33 2.35 2.42 2.50 2.55 2.60 2.66
The bands nearest the Fermi level, in eV from it, for the down spin:
Γ: -0.76 -0.67 -0.63 -0.56 -0.51 -0.45 -0.28 -0.21 0.24 0.45 1.08 2.13 2.41 2.67 2.75 2.88
X: -0.83 -0.71 -0.66 -0.64 -0.57 -0.46 -0.21 0.03 0.13 0.32 0.34 0.94 1.02 1.09 1.31 1.35
Y: -0.76 -0.67 -0.63 -0.56 -0.51 -0.45 -0.28 -0.21 0.24 0.45 1.08 2.13 2.41 2.68 2.75 2.86
Z: -0.77 -0.73 -0.71 -0.68 -0.50 -0.10 0.07 0.09 0.11 0.18 0.36 1.65 2.08 2.12 2.65 2.72
R_2: -0.89 -0.87 -0.86 -0.82 -0.79 -0.69 -0.64 -0.21 0.00 0.11 0.33 2.80 2.83 2.89 2.93 2.94
T_2: -0.77 -0.73 -0.71 -0.68 -0.50 -0.10 0.07 0.09 0.11 0.18 0.36 1.65 2.08 2.12 2.65 2.73
U_2: -0.89 -0.87 -0.86 -0.82 -0.79 -0.69 -0.64 -0.21 0.00 0.11 0.33 2.80 2.83 2.89 2.93 2.94
V_2: -0.83 -0.71 -0.66 -0.64 -0.57 -0.46 -0.21 0.03 0.13 0.32 0.34 0.94 1.02 1.09 1.31 1.35
0.5 of the way from Γ to X: -0.79 -0.67 -0.62 -0.42 -0.40 -0.30 -0.12 0.00 0.28 0.30 0.70 2.40 2.42 2.50 2.56 2.60
0.5 of the way from Y to Γ: -0.76 -0.67 -0.63 -0.56 -0.51 -0.45 -0.28 -0.21 0.24 0.45 1.08 2.13 2.41 2.68 2.75 2.87
0.5 of the way from Γ to Z: -0.81 -0.80 -0.76 -0.72 -0.69 -0.54 -0.49 -0.38 0.14 0.16 0.41 2.39 2.55 2.58 2.68 2.80
0.5 of the way from R_2 to Γ: -0.84 -0.81 -0.78 -0.70 -0.60 -0.56 -0.42 -0.23 0.07 0.19 0.36 2.05 2.12 2.17 2.65 2.69
0.5 of the way from Γ to T_2: -0.81 -0.80 -0.76 -0.72 -0.69 -0.54 -0.49 -0.38 0.14 0.16 0.41 2.39 2.55 2.57 2.68 2.80
0.5 of the way from U_2 to Γ: -0.84 -0.81 -0.78 -0.70 -0.60 -0.56 -0.42 -0.23 0.07 0.19 0.36 2.05 2.12 2.17 2.65 2.69
0.5 of the way from Γ to V_2: -0.79 -0.67 -0.62 -0.42 -0.40 -0.30 -0.12 0.00 0.28 0.30 0.70 2.39 2.43 2.50 2.56 2.61
The density of states per eV and atom, smeared by 0.1 eV, against the energy in eV from the Fermi level. An orbital's share counts only what lies in the atoms' spheres. Energies with no states are left out. Columns: total, N s, N p, Se p, Yb d, Yb f, Pb s, Pb p, up, down.
-8.0: 0.27 0.01 0.01 0.01 0.00 0.00 0.14 0.00 0.13 0.13
-7.8: 0.32 0.01 0.03 0.01 0.00 0.00 0.16 0.00 0.16 0.16
-7.6: 0.59 0.01 0.26 0.01 0.00 0.00 0.13 0.00 0.29 0.29
-7.4: 1.17 0.01 0.74 0.00 0.00 0.00 0.07 0.00 0.58 0.59
-7.2: 1.27 0.01 0.88 0.00 0.00 0.00 0.04 0.00 0.64 0.64
-7.0: 0.94 0.00 0.67 0.00 0.00 0.00 0.02 0.00 0.47 0.47
-6.8: 0.11 0.00 0.07 0.00 0.00 0.00 0.01 0.00 0.05 0.05
-6.6: 0.02 0.00 0.01 0.00 0.00 0.00 0.00 0.00 0.01 0.01
-6.4: 0.07 0.00 0.05 0.00 0.00 0.00 0.00 0.00 0.04 0.04
-6.2: 0.27 0.02 0.19 0.00 0.00 0.00 0.00 0.00 0.13 0.13
-6.0: 0.68 0.05 0.49 0.00 0.00 0.00 0.00 0.00 0.34 0.34
-5.8: 0.64 0.05 0.47 0.00 0.00 0.00 0.00 0.00 0.32 0.32
-5.6: 0.13 0.01 0.10 0.00 0.00 0.00 0.00 0.00 0.07 0.07
-5.0: 0.02 0.00 0.00 0.00 0.00 0.00 0.00 0.00 0.01 0.01
-4.8: 0.02 0.00 0.00 0.00 0.00 0.00 0.00 0.00 0.01 0.01
-4.6: 0.06 0.00 0.00 0.01 0.00 0.00 0.00 0.01 0.03 0.03
-4.4: 0.09 0.00 0.01 0.02 0.00 0.00 0.00 0.01 0.04 0.04
-4.2: 0.12 0.00 0.01 0.02 0.00 0.00 0.00 0.01 0.06 0.05
-4.0: 0.28 0.00 0.03 0.06 0.01 0.00 0.00 0.02 0.15 0.13
-3.8: 0.29 0.00 0.04 0.06 0.01 0.01 0.00 0.02 0.15 0.14
-3.6: 0.27 0.00 0.04 0.05 0.01 0.02 0.00 0.01 0.14 0.13
-3.4: 0.47 0.00 0.06 0.08 0.01 0.07 0.00 0.02 0.25 0.21
-3.2: 0.77 0.00 0.08 0.08 0.01 0.33 0.00 0.02 0.44 0.34
-3.0: 0.83 0.00 0.09 0.09 0.02 0.35 0.01 0.02 0.52 0.31
-2.8: 0.57 0.00 0.09 0.08 0.02 0.14 0.01 0.02 0.33 0.24
-2.6: 0.65 0.00 0.14 0.06 0.02 0.14 0.01 0.02 0.35 0.30
-2.4: 0.91 0.00 0.18 0.08 0.03 0.30 0.01 0.03 0.49 0.42
-2.2: 1.42 0.00 0.19 0.10 0.03 0.75 0.01 0.02 0.78 0.64
-2.0: 2.62 0.00 0.17 0.10 0.03 1.98 0.01 0.02 1.38 1.24
-1.8: 3.15 0.00 0.14 0.10 0.03 2.55 0.01 0.02 1.98 1.17
-1.6: 1.83 0.00 0.16 0.09 0.03 1.25 0.01 0.02 1.01 0.82
-1.4: 1.16 0.00 0.16 0.07 0.03 0.64 0.01 0.02 0.56 0.60
-1.2: 1.11 0.00 0.15 0.08 0.02 0.60 0.01 0.02 0.50 0.60
-1.0: 1.53 0.00 0.13 0.08 0.02 1.07 0.02 0.01 0.61 0.92
-0.8: 1.43 0.00 0.13 0.08 0.02 0.97 0.02 0.01 0.43 1.00
-0.6: 0.83 0.00 0.13 0.08 0.02 0.38 0.02 0.01 0.32 0.51
-0.4: 0.52 0.00 0.11 0.06 0.02 0.17 0.02 0.01 0.22 0.31
-0.2: 0.30 0.00 0.06 0.04 0.01 0.10 0.01 0.00 0.11 0.19
0.0: 0.33 0.00 0.02 0.01 0.00 0.25 0.01 0.00 0.10 0.23
0.2: 0.43 0.00 0.03 0.01 0.01 0.35 0.00 0.00 0.12 0.31
0.4: 0.18 0.00 0.02 0.00 0.00 0.13 0.00 0.00 0.03 0.15
0.6: 0.04 0.00 0.01 0.00 0.00 0.03 0.00 0.00 0.00 0.04
0.8: 0.02 0.00 0.00 0.00 0.00 0.01 0.00 0.00 0.00 0.02
1.0: 0.03 0.00 0.00 0.00 0.00 0.00 0.00 0.01 0.01 0.02
1.2: 0.03 0.00 0.00 0.00 0.00 0.00 0.00 0.01 0.02 0.02
1.4: 0.08 0.00 0.00 0.00 0.01 0.00 0.00 0.02 0.04 0.04
1.6: 0.10 0.00 0.01 0.00 0.01 0.00 0.00 0.03 0.05 0.05
1.8: 0.08 0.00 0.00 0.00 0.00 0.00 0.00 0.02 0.04 0.04
2.0: 0.06 0.00 0.01 0.00 0.00 0.00 0.00 0.01 0.03 0.03
2.2: 0.21 0.00 0.03 0.01 0.01 0.00 0.00 0.04 0.11 0.10
2.4: 0.44 0.00 0.11 0.01 0.02 0.00 0.00 0.06 0.22 0.21
2.6: 0.70 0.00 0.27 0.01 0.02 0.00 0.00 0.04 0.35 0.35
2.8: 1.00 0.00 0.43 0.02 0.03 0.00 0.00 0.05 0.50 0.50
3.0: 0.85 0.00 0.38 0.01 0.03 0.00 0.00 0.04 0.43 0.43
3.2: 0.85 0.00 0.40 0.01 0.04 0.00 0.00 0.04 0.43 0.42
3.4: 0.79 0.00 0.35 0.02 0.04 0.00 0.00 0.05 0.40 0.39
3.6: 0.62 0.00 0.23 0.01 0.04 0.00 0.00 0.06 0.31 0.31
3.8: 0.39 0.00 0.07 0.01 0.04 0.00 0.00 0.06 0.20 0.19
4.0: 0.40 0.01 0.05 0.02 0.05 0.00 0.01 0.06 0.20 0.19
4.2: 0.45 0.01 0.05 0.03 0.06 0.00 0.01 0.07 0.22 0.23
4.4: 0.40 0.00 0.03 0.03 0.06 0.00 0.01 0.06 0.19 0.21
4.6: 0.29 0.00 0.02 0.02 0.04 0.00 0.00 0.04 0.15 0.14
4.8: 0.35 0.00 0.02 0.03 0.06 0.00 0.00 0.04 0.18 0.17
5.0: 0.40 0.00 0.03 0.03 0.08 0.00 0.00 0.04 0.20 0.20
5.2: 0.49 0.00 0.03 0.03 0.09 0.00 0.01 0.06 0.25 0.24
5.4: 0.47 0.00 0.03 0.03 0.09 0.00 0.00 0.05 0.23 0.24
5.6: 0.39 0.00 0.02 0.02 0.08 0.00 0.00 0.04 0.20 0.19
5.8: 0.41 0.00 0.02 0.02 0.10 0.00 0.00 0.03 0.20 0.21
6.0: 0.41 0.00 0.02 0.02 0.10 0.00 0.00 0.04 0.21 0.20
6.2: 0.48 0.01 0.03 0.02 0.13 0.00 0.00 0.03 0.24 0.23
6.4: 0.42 0.01 0.02 0.01 0.12 0.00 0.00 0.03 0.21 0.21
6.6: 0.37 0.01 0.02 0.01 0.10 0.00 0.00 0.03 0.18 0.18
6.8: 0.47 0.01 0.03 0.01 0.12 0.00 0.00 0.03 0.24 0.23

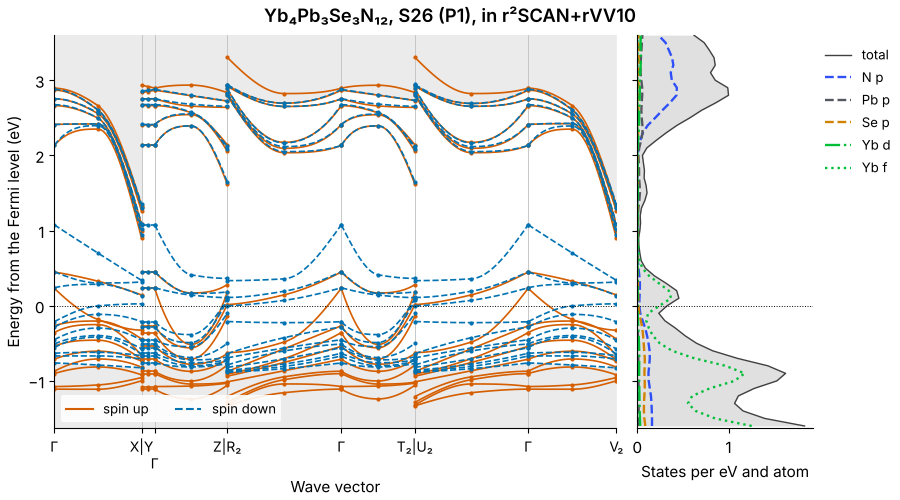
Bands and density of states of S26, in its cell of 22 atoms. It is a metal. Dots are calculated levels and lines join them in order of energy; only 16 bands round the Fermi level were kept for each spin, and any others lie in the grey areas.

S34, an ordered state, has 22 atoms in the cell that was calculated.
Its relaxation, from the learned potential's structure, with the volume in Å³/atom, the pressure in GPa, the largest force in eV/Å and the energy in meV/atom above the last step's:
22.231 +0.49 0.208 +1.20
22.677 +0.16 0.276 +1.23
21.817 +0.75 0.241 +1.15
21.986 +0.43 0.172 -0.54
22.168 +0.27 0.169 -0.62
21.932 +0.34 0.086 -0.20
21.755 +0.44 0.099 0.00
The relaxation didn't finish. Its last structure:
P1; a 3.919, b 4.663, c 26.712, α 91.9, β 91.1, γ 90.0
Yb 0.123 0.007 0.142
Yb 0.094 0.462 0.903
Yb 0.616 0.499 0.094
Yb 0.588 0.953 0.860
Pb 0.106 0.980 0.997
Pb 0.131 0.526 0.230
Pb 0.570 0.436 0.769
Se 0.628 0.004 0.228
Se 0.074 0.932 0.776
Se 0.603 0.477 0.988
N 0.136 0.491 0.555
N 0.516 0.269 0.365
N 0.587 0.455 0.857
N 0.615 0.000 0.100
N 0.110 0.760 0.440
N 0.488 0.006 0.649
N 0.613 0.796 0.647
N 0.967 0.951 0.452
N 0.094 0.966 0.907
N 0.122 0.505 0.138
N 0.661 0.438 0.348
N 0.988 0.299 0.563
Yb has 4 N at 2.25–2.35 Å; Pb has 1 N at 2.36–2.45 Å; N–N contacts of 1.10 Å.
By those neighbours, the Yb polyhedra share corners and edges with one another and form sheets; no two Pb share an anion; no two Se share an anion. All the bonds between cations and anions together form isolated groups and sheets.

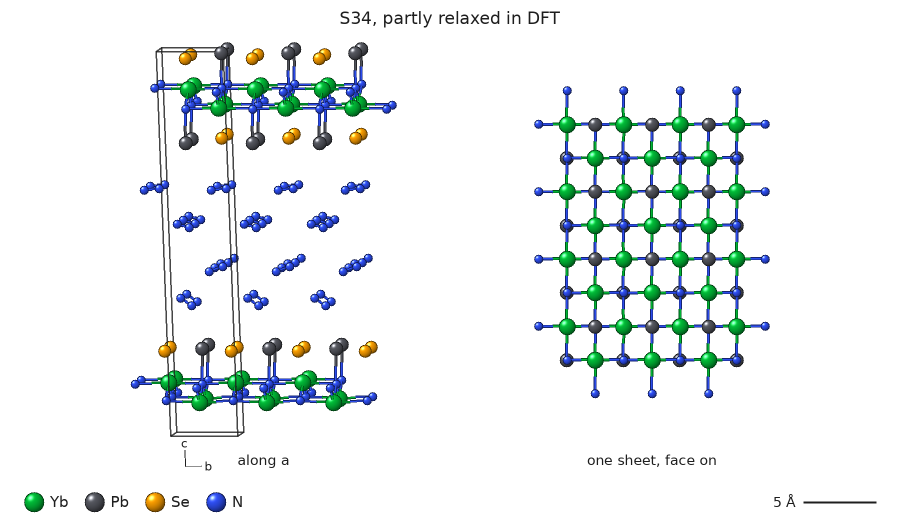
S34, partly relaxed in DFT, seen along a (left) and as one sheet, face on (right), with its conventional cell outlined.

Volume 22.17 Å³/atom. Energy +7.4 meV/atom above DFT's lowest, where the learned potential had +1.9 above its own lowest of these.
On the final k-mesh, 9×7×2, the largest force is 0.207 eV/Å.
It is a metal, with 0.334 states per eV and atom at the Fermi level (0.027 up and 0.308 down), whose weight in the atoms' spheres is 80% Yb f, 9% N p and 5% Se p.
The net moment's size is 3.82 μB for the 22 atoms, with N 0.00 to 0.20 and Yb 0.73 to 0.77 in the atoms' spheres.
The relaxation and the bands in r²SCAN+rVV10 took 25666 s on 16 CPU cores (AMD EPYC), not counting earlier runs of it.
The bands nearest the Fermi level, in eV from it, for the up spin:
Γ: -1.39 -1.23 -1.01 -0.92 -0.61 -0.54 -0.45 -0.19 0.29 2.41 2.44 2.59 2.68 2.85 2.95 3.08
X: -1.50 -1.38 -1.11 -0.97 -0.81 -0.76 -0.25 0.14 0.29 1.50 1.94 2.10 2.54 2.68 2.83 2.89
Y: -1.09 -1.00 -0.92 -0.88 -0.84 -0.81 -0.72 -0.46 -0.34 0.90 0.95 1.14 1.28 1.29 1.32 2.40
Z: -1.39 -1.23 -1.01 -0.92 -0.61 -0.54 -0.45 -0.19 0.29 2.41 2.45 2.58 2.69 2.86 2.96 3.05
R_2: -1.72 -1.50 -1.50 -1.41 -1.32 -1.31 -1.24 -0.93 -0.66 2.78 2.84 2.85 2.93 3.01 3.17 3.28
T_2: -1.09 -1.00 -0.92 -0.88 -0.84 -0.81 -0.72 -0.46 -0.34 0.90 0.95 1.14 1.28 1.29 1.32 2.40
U_2: -1.50 -1.38 -1.11 -0.97 -0.81 -0.76 -0.25 0.14 0.29 1.50 1.94 2.10 2.54 2.68 2.83 2.88
V_2: -1.72 -1.50 -1.50 -1.41 -1.32 -1.31 -1.24 -0.93 -0.66 2.78 2.84 2.85 2.93 3.01 3.17 3.28
0.5 of the way from Γ to X: -1.49 -1.36 -1.35 -1.13 -0.89 -0.81 -0.78 -0.69 -0.67 2.41 2.51 2.60 2.68 2.82 2.90 2.99
0.5 of the way from Y to Γ: -1.20 -1.16 -0.93 -0.72 -0.50 -0.48 -0.31 -0.26 -0.17 2.25 2.45 2.49 2.62 2.65 2.68 2.75
0.5 of the way from Γ to Z: -1.39 -1.23 -1.01 -0.92 -0.61 -0.54 -0.45 -0.19 0.29 2.41 2.44 2.58 2.69 2.85 2.95 3.06
0.5 of the way from R_2 to Γ: -1.40 -1.37 -1.20 -1.10 -0.89 -0.84 -0.74 -0.61 -0.53 2.00 2.05 2.25 2.63 2.71 2.77 2.91
0.5 of the way from Γ to T_2: -1.20 -1.16 -0.93 -0.72 -0.50 -0.48 -0.31 -0.26 -0.17 2.25 2.46 2.49 2.61 2.65 2.68 2.76
0.5 of the way from U_2 to Γ: -1.49 -1.36 -1.35 -1.13 -0.89 -0.81 -0.78 -0.69 -0.67 2.41 2.51 2.60 2.68 2.81 2.92 3.00
0.5 of the way from Γ to V_2: -1.41 -1.37 -1.19 -1.09 -0.89 -0.85 -0.74 -0.60 -0.53 2.02 2.06 2.24 2.66 2.72 2.80 2.87
The bands nearest the Fermi level, in eV from it, for the down spin:
Γ: -0.81 -0.67 -0.63 -0.52 -0.49 -0.37 -0.30 -0.22 0.17 0.19 0.70 1.14 2.41 2.45 2.60 2.74
X: -0.80 -0.77 -0.68 -0.66 -0.57 -0.20 0.02 0.07 0.07 0.14 0.23 0.35 1.54 1.97 2.14 2.56
Y: -0.76 -0.69 -0.67 -0.54 -0.50 -0.46 -0.24 -0.04 0.12 0.17 0.31 0.36 0.94 0.99 1.18 1.33
Z: -0.81 -0.67 -0.63 -0.52 -0.49 -0.37 -0.30 -0.22 0.17 0.19 0.70 1.14 2.41 2.45 2.59 2.74
R_2: -0.91 -0.89 -0.84 -0.81 -0.78 -0.72 -0.67 -0.30 0.02 0.04 0.10 0.28 2.80 2.85 2.86 2.94
T_2: -0.76 -0.69 -0.67 -0.54 -0.50 -0.46 -0.24 -0.04 0.12 0.17 0.31 0.36 0.94 0.99 1.18 1.33
U_2: -0.80 -0.77 -0.68 -0.66 -0.57 -0.20 0.02 0.07 0.07 0.14 0.23 0.35 1.54 1.97 2.14 2.56
V_2: -0.91 -0.89 -0.84 -0.81 -0.78 -0.72 -0.67 -0.30 0.02 0.04 0.10 0.28 2.80 2.85 2.86 2.94
0.5 of the way from Γ to X: -0.86 -0.81 -0.75 -0.69 -0.65 -0.54 -0.47 -0.42 0.08 0.11 0.28 0.40 2.45 2.52 2.61 2.69
0.5 of the way from Y to Γ: -0.76 -0.69 -0.62 -0.45 -0.40 -0.15 -0.12 -0.03 0.21 0.24 0.49 0.73 2.30 2.46 2.52 2.62
0.5 of the way from Γ to Z: -0.81 -0.67 -0.63 -0.52 -0.49 -0.37 -0.30 -0.22 0.17 0.19 0.70 1.14 2.41 2.45 2.59 2.74
0.5 of the way from R_2 to Γ: -0.84 -0.82 -0.80 -0.67 -0.61 -0.52 -0.46 -0.28 0.09 0.18 0.20 0.33 2.02 2.08 2.27 2.64
0.5 of the way from Γ to T_2: -0.76 -0.69 -0.62 -0.45 -0.40 -0.15 -0.12 -0.03 0.21 0.24 0.49 0.73 2.30 2.46 2.52 2.62
0.5 of the way from U_2 to Γ: -0.86 -0.81 -0.75 -0.69 -0.65 -0.54 -0.47 -0.42 0.08 0.11 0.28 0.40 2.45 2.52 2.61 2.68
0.5 of the way from Γ to V_2: -0.86 -0.83 -0.77 -0.64 -0.57 -0.55 -0.38 -0.25 0.09 0.11 0.21 0.32 2.04 2.10 2.26 2.67
The density of states per eV and atom, smeared by 0.1 eV, against the energy in eV from the Fermi level. An orbital's share counts only what lies in the atoms' spheres. Energies with no states are left out. Columns: total, N s, N p, Se p, Yb d, Yb f, Pb s, Pb p, up, down.
-8.0: 0.30 0.01 0.01 0.01 0.00 0.00 0.16 0.00 0.15 0.15
-7.8: 0.26 0.01 0.02 0.01 0.00 0.00 0.13 0.00 0.13 0.13
-7.6: 0.48 0.01 0.21 0.01 0.00 0.00 0.11 0.00 0.24 0.24
-7.4: 1.17 0.01 0.76 0.00 0.00 0.00 0.06 0.00 0.59 0.59
-7.2: 1.38 0.01 0.96 0.00 0.00 0.00 0.03 0.00 0.69 0.69
-7.0: 0.90 0.00 0.64 0.00 0.00 0.00 0.02 0.00 0.45 0.45
-6.8: 0.09 0.00 0.06 0.00 0.00 0.00 0.01 0.00 0.05 0.05
-6.6: 0.01 0.00 0.01 0.00 0.00 0.00 0.00 0.00 0.01 0.01
-6.4: 0.09 0.01 0.06 0.00 0.00 0.00 0.00 0.00 0.04 0.04
-6.2: 0.30 0.02 0.21 0.00 0.00 0.00 0.00 0.00 0.15 0.15
-6.0: 0.67 0.05 0.49 0.00 0.00 0.00 0.00 0.00 0.34 0.34
-5.8: 0.67 0.06 0.49 0.00 0.00 0.00 0.00 0.00 0.34 0.34
-5.6: 0.08 0.01 0.06 0.00 0.00 0.00 0.00 0.00 0.04 0.04
-5.2: 0.01 0.00 0.00 0.00 0.00 0.00 0.00 0.00 0.00 0.00
-5.0: 0.02 0.00 0.00 0.01 0.00 0.00 0.00 0.00 0.01 0.01
-4.8: 0.03 0.00 0.00 0.01 0.00 0.00 0.00 0.00 0.02 0.01
-4.6: 0.08 0.00 0.00 0.02 0.00 0.00 0.00 0.01 0.04 0.04
-4.4: 0.08 0.00 0.01 0.02 0.00 0.00 0.00 0.01 0.04 0.04
-4.2: 0.15 0.00 0.01 0.03 0.00 0.00 0.00 0.01 0.08 0.06
-4.0: 0.30 0.00 0.03 0.06 0.01 0.00 0.00 0.02 0.16 0.14
-3.8: 0.27 0.00 0.03 0.06 0.01 0.01 0.00 0.02 0.14 0.13
-3.6: 0.29 0.00 0.04 0.05 0.01 0.02 0.00 0.01 0.16 0.13
-3.4: 0.50 0.00 0.06 0.08 0.01 0.09 0.00 0.02 0.32 0.18
-3.2: 0.78 0.00 0.08 0.08 0.01 0.35 0.00 0.02 0.57 0.22
-3.0: 0.81 0.00 0.09 0.08 0.02 0.35 0.01 0.02 0.57 0.24
-2.8: 0.57 0.00 0.09 0.08 0.02 0.11 0.01 0.02 0.33 0.24
-2.6: 0.65 0.00 0.14 0.06 0.02 0.14 0.01 0.02 0.38 0.26
-2.4: 0.95 0.00 0.18 0.08 0.03 0.31 0.01 0.03 0.54 0.41
-2.2: 1.47 0.00 0.19 0.10 0.03 0.79 0.01 0.02 0.93 0.54
-2.0: 2.75 0.00 0.16 0.11 0.03 2.13 0.01 0.02 1.84 0.91
-1.8: 3.15 0.00 0.14 0.10 0.03 2.57 0.01 0.02 2.09 1.06
-1.6: 1.64 0.00 0.15 0.08 0.03 1.10 0.01 0.02 0.83 0.81
-1.4: 1.08 0.00 0.16 0.07 0.03 0.56 0.01 0.01 0.47 0.61
-1.2: 1.05 0.00 0.15 0.08 0.02 0.55 0.01 0.02 0.38 0.67
-1.0: 1.68 0.00 0.13 0.08 0.02 1.22 0.02 0.01 0.33 1.35
-0.8: 1.36 0.00 0.13 0.08 0.02 0.91 0.02 0.01 0.31 1.05
-0.6: 0.79 0.00 0.14 0.08 0.02 0.34 0.02 0.01 0.28 0.51
-0.4: 0.53 0.00 0.11 0.06 0.02 0.18 0.02 0.01 0.19 0.34
-0.2: 0.28 0.00 0.06 0.03 0.01 0.09 0.01 0.00 0.08 0.19
0.0: 0.31 0.00 0.02 0.01 0.00 0.23 0.01 0.00 0.02 0.29
0.2: 0.46 0.00 0.03 0.01 0.01 0.37 0.00 0.00 0.01 0.45
0.4: 0.14 0.00 0.02 0.00 0.00 0.10 0.00 0.00 0.00 0.14
0.6: 0.05 0.00 0.01 0.00 0.00 0.03 0.00 0.00 0.00 0.05
0.8: 0.02 0.00 0.01 0.00 0.00 0.01 0.00 0.00 0.00 0.02
1.0: 0.03 0.00 0.00 0.00 0.00 0.00 0.00 0.01 0.01 0.02
1.2: 0.03 0.00 0.00 0.00 0.00 0.00 0.00 0.01 0.01 0.02
1.4: 0.07 0.00 0.00 0.00 0.00 0.00 0.00 0.02 0.04 0.03
1.6: 0.11 0.00 0.01 0.00 0.01 0.00 0.00 0.03 0.05 0.06
1.8: 0.07 0.00 0.00 0.00 0.00 0.00 0.00 0.02 0.03 0.04
2.0: 0.08 0.00 0.01 0.00 0.00 0.00 0.00 0.02 0.04 0.04
2.2: 0.19 0.00 0.01 0.01 0.01 0.00 0.00 0.05 0.10 0.09
2.4: 0.41 0.00 0.10 0.01 0.02 0.00 0.00 0.06 0.21 0.20
2.6: 0.73 0.00 0.27 0.01 0.02 0.00 0.00 0.05 0.36 0.36
2.8: 0.96 0.00 0.42 0.02 0.03 0.00 0.01 0.05 0.48 0.48
3.0: 0.92 0.00 0.44 0.01 0.02 0.00 0.00 0.04 0.47 0.46
3.2: 0.93 0.00 0.44 0.02 0.04 0.00 0.00 0.04 0.48 0.45
3.4: 0.75 0.00 0.32 0.02 0.04 0.00 0.00 0.05 0.38 0.37
3.6: 0.52 0.00 0.17 0.01 0.04 0.00 0.00 0.06 0.28 0.24
3.8: 0.35 0.00 0.06 0.01 0.04 0.00 0.00 0.05 0.18 0.17
4.0: 0.38 0.01 0.05 0.02 0.05 0.00 0.01 0.06 0.20 0.18
4.2: 0.43 0.01 0.05 0.02 0.05 0.00 0.01 0.06 0.21 0.22
4.4: 0.37 0.00 0.03 0.03 0.05 0.00 0.00 0.05 0.18 0.19
4.6: 0.28 0.00 0.02 0.02 0.04 0.00 0.00 0.04 0.13 0.15
4.8: 0.33 0.00 0.03 0.02 0.06 0.00 0.00 0.03 0.17 0.16
5.0: 0.33 0.00 0.02 0.02 0.06 0.00 0.00 0.04 0.17 0.16
5.2: 0.42 0.00 0.03 0.03 0.08 0.00 0.00 0.05 0.21 0.21
5.4: 0.38 0.00 0.02 0.03 0.07 0.00 0.00 0.04 0.19 0.19
5.6: 0.35 0.00 0.02 0.02 0.07 0.00 0.00 0.03 0.16 0.19
5.8: 0.26 0.00 0.01 0.01 0.06 0.00 0.00 0.02 0.12 0.14
6.0: 0.35 0.01 0.02 0.01 0.08 0.00 0.00 0.02 0.17 0.18
6.2: 0.35 0.01 0.02 0.01 0.07 0.00 0.00 0.02 0.18 0.17
6.4: 0.41 0.01 0.02 0.01 0.09 0.00 0.00 0.02 0.21 0.20
6.6: 0.37 0.01 0.02 0.01 0.07 0.00 0.00 0.02 0.18 0.19
6.8: 0.39 0.01 0.02 0.01 0.07 0.00 0.00 0.02 0.18 0.21
7.0: 0.32 0.01 0.02 0.01 0.07 0.00 0.00 0.01 0.16 0.16
7.2: 0.38 0.01 0.02 0.01 0.10 0.00 0.00 0.02 0.19 0.19
7.4: 0.37 0.01 0.02 0.01 0.10 0.00 0.00 0.02 0.18 0.19
7.6: 0.32 0.01 0.02 0.01 0.09 0.00 0.00 0.01 0.18 0.15

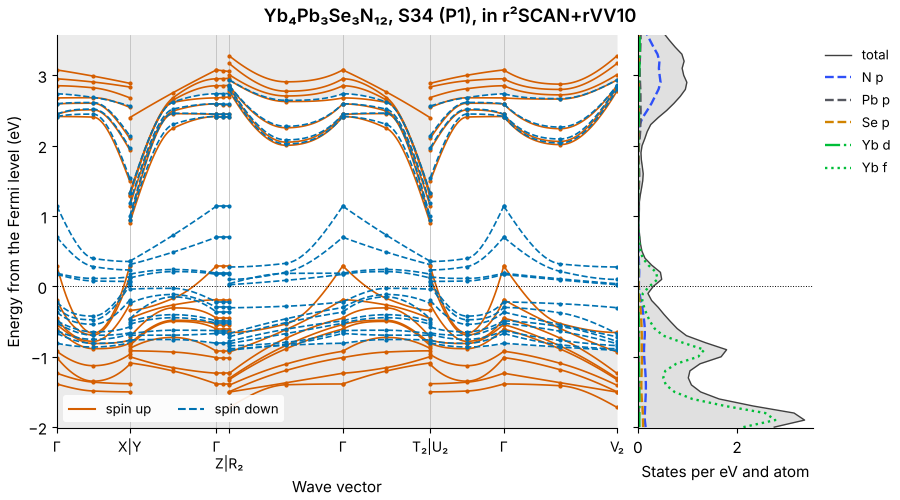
Bands and density of states of S34, in its cell of 22 atoms. It is a metal. Dots are calculated levels and lines join them in order of energy; only 16 bands round the Fermi level were kept for each spin, and any others lie in the grey areas.

S40, an ordered state, has 22 atoms in the cell that was calculated.
Its relaxation, from the learned potential's structure, with the volume in Å³/atom, the pressure in GPa, the largest force in eV/Å and the energy in meV/atom above the last step's:
22.497 +0.48 0.211 +1.59
22.949 +0.15 0.372 +1.65
23.060 -0.27 0.167 -0.02
22.937 -0.12 0.113 -0.82
22.905 -0.05 0.174 -0.62
22.706 +0.15 0.213 -0.93
22.414 +0.37 0.287 0.00
The relaxation didn't finish. Its last structure:
P1; a 3.912, b 4.673, c 27.431, α 85.2, β 88.5, γ 90.0
Yb 0.697 0.461 0.854
Yb 0.661 0.841 0.089
Yb 0.189 0.938 0.900
Yb 0.154 0.319 0.132
Pb 0.679 0.389 0.998
Pb 0.134 0.774 0.220
Pb 0.710 0.007 0.768
Se 0.216 0.473 0.770
Se 0.177 0.887 0.005
Se 0.637 0.269 0.214
N 0.511 0.867 0.463
N 0.355 0.793 0.639
N 0.153 0.816 0.133
N 0.191 0.443 0.895
N 0.366 0.042 0.478
N 0.453 0.402 0.360
N 0.596 0.583 0.341
N 0.785 0.325 0.569
N 0.662 0.346 0.086
N 0.696 0.955 0.857
N 0.209 0.957 0.657
N 0.922 0.522 0.555
Yb has 4 N at 2.25–2.36 Å; Pb has 1 N at 2.37–2.45 Å; N–N contacts of 1.10 Å.
By those neighbours, the Yb polyhedra share corners and edges with one another and form sheets; no two Pb share an anion; no two Se share an anion. All the bonds between cations and anions together form isolated groups and sheets.

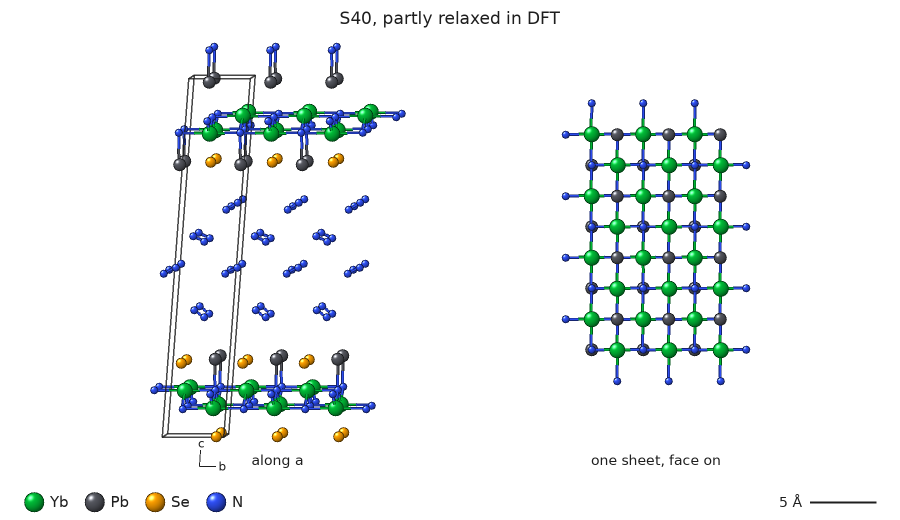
S40, partly relaxed in DFT, seen along a (left) and as one sheet, face on (right), with its conventional cell outlined.

Volume 22.71 Å³/atom. Energy +8.7 meV/atom above DFT's lowest, where the learned potential had +2.7 above its own lowest of these.
On the final k-mesh, 9×7×2, the largest force is 0.160 eV/Å.
It is a metal, with 0.334 states per eV and atom at the Fermi level (0.027 up and 0.306 down), whose weight in the atoms' spheres is 80% Yb f, 9% N p and 5% Se p.
The net moment's size is 3.83 μB for the 22 atoms, with N 0.00 to 0.23 and Yb 0.72 to 0.76 in the atoms' spheres.
The relaxation and the bands in r²SCAN+rVV10 took 40880 s on 16 CPU cores (AMD EPYC), not counting earlier runs of it.
The bands nearest the Fermi level, in eV from it, for the up spin:
Γ: -1.36 -1.22 -1.08 -0.92 -0.62 -0.59 -0.47 -0.18 0.29 2.35 2.44 2.57 2.67 2.72 2.89 2.94
X: -1.49 -1.38 -1.11 -0.99 -0.81 -0.78 -0.15 0.15 0.29 1.55 1.97 2.04 2.58 2.68 2.79 2.83
Y: -1.06 -0.99 -0.98 -0.90 -0.86 -0.79 -0.71 -0.47 -0.32 0.96 0.99 1.06 1.22 1.25 1.30 2.38
Z: -1.36 -1.22 -1.08 -0.92 -0.62 -0.59 -0.47 -0.18 0.29 2.35 2.43 2.59 2.66 2.72 2.87 2.95
R_2: -1.68 -1.50 -1.48 -1.37 -1.34 -1.29 -1.22 -0.96 -0.65 2.76 2.81 2.84 2.92 2.93 3.20 3.21
T_2: -1.06 -0.99 -0.98 -0.90 -0.86 -0.79 -0.71 -0.47 -0.32 0.96 0.99 1.06 1.22 1.25 1.30 2.37
U_2: -1.49 -1.38 -1.11 -0.99 -0.81 -0.78 -0.15 0.15 0.29 1.55 1.97 2.04 2.58 2.69 2.80 2.82
V_2: -1.68 -1.50 -1.48 -1.37 -1.34 -1.29 -1.22 -0.96 -0.65 2.76 2.81 2.84 2.92 2.93 3.20 3.21
0.5 of the way from Γ to X: -1.48 -1.37 -1.34 -1.11 -0.89 -0.82 -0.79 -0.72 -0.70 2.45 2.52 2.56 2.74 2.76 2.81 2.96
0.5 of the way from Y to Γ: -1.20 -1.13 -0.99 -0.73 -0.52 -0.48 -0.33 -0.26 -0.16 2.29 2.40 2.52 2.54 2.59 2.65 2.71
0.5 of the way from Γ to Z: -1.36 -1.22 -1.08 -0.92 -0.62 -0.59 -0.47 -0.18 0.29 2.35 2.43 2.58 2.66 2.72 2.88 2.95
0.5 of the way from R_2 to Γ: -1.39 -1.35 -1.20 -1.09 -0.90 -0.84 -0.75 -0.60 -0.55 2.03 2.09 2.17 2.60 2.72 2.78 2.85
0.5 of the way from Γ to T_2: -1.20 -1.13 -0.99 -0.73 -0.52 -0.48 -0.33 -0.26 -0.16 2.29 2.41 2.52 2.54 2.59 2.66 2.70
0.5 of the way from U_2 to Γ: -1.48 -1.37 -1.34 -1.11 -0.89 -0.82 -0.79 -0.72 -0.70 2.45 2.51 2.56 2.74 2.76 2.82 2.98
0.5 of the way from Γ to V_2: -1.40 -1.36 -1.21 -1.09 -0.90 -0.85 -0.76 -0.59 -0.53 2.02 2.07 2.18 2.60 2.68 2.77 2.85
The bands nearest the Fermi level, in eV from it, for the down spin:
Γ: -0.75 -0.64 -0.61 -0.56 -0.50 -0.41 -0.31 -0.21 0.17 0.23 0.72 1.14 2.35 2.44 2.58 2.70
X: -0.76 -0.72 -0.70 -0.66 -0.56 -0.11 0.02 0.09 0.10 0.17 0.23 0.36 1.59 2.00 2.08 2.59
Y: -0.74 -0.65 -0.62 -0.60 -0.52 -0.47 -0.24 0.00 0.12 0.20 0.35 0.37 1.00 1.03 1.08 1.28
Z: -0.75 -0.64 -0.61 -0.56 -0.50 -0.41 -0.31 -0.21 0.17 0.23 0.72 1.14 2.35 2.44 2.59 2.69
R_2: -0.88 -0.86 -0.83 -0.80 -0.77 -0.69 -0.64 -0.24 0.01 0.02 0.13 0.30 2.76 2.81 2.85 2.93
T_2: -0.74 -0.65 -0.62 -0.60 -0.52 -0.47 -0.24 0.00 0.12 0.20 0.35 0.37 1.00 1.03 1.08 1.28
U_2: -0.76 -0.72 -0.70 -0.66 -0.56 -0.11 0.02 0.09 0.10 0.17 0.23 0.36 1.59 2.00 2.08 2.59
V_2: -0.88 -0.86 -0.83 -0.80 -0.77 -0.69 -0.64 -0.24 0.01 0.02 0.13 0.30 2.76 2.81 2.85 2.93
0.5 of the way from Γ to X: -0.82 -0.77 -0.76 -0.71 -0.62 -0.58 -0.48 -0.41 0.08 0.14 0.29 0.42 2.46 2.54 2.58 2.74
0.5 of the way from Y to Γ: -0.74 -0.66 -0.62 -0.41 -0.38 -0.23 -0.12 -0.03 0.20 0.28 0.50 0.74 2.34 2.42 2.53 2.57
0.5 of the way from Γ to Z: -0.75 -0.64 -0.61 -0.56 -0.50 -0.41 -0.31 -0.21 0.17 0.23 0.72 1.14 2.35 2.44 2.59 2.69
0.5 of the way from R_2 to Γ: -0.82 -0.81 -0.76 -0.68 -0.60 -0.53 -0.42 -0.25 0.05 0.19 0.21 0.36 2.05 2.12 2.19 2.60
0.5 of the way from Γ to T_2: -0.74 -0.66 -0.62 -0.41 -0.38 -0.23 -0.12 -0.03 0.20 0.28 0.50 0.74 2.33 2.42 2.53 2.56
0.5 of the way from U_2 to Γ: -0.82 -0.77 -0.76 -0.71 -0.62 -0.58 -0.48 -0.41 0.08 0.14 0.29 0.42 2.46 2.55 2.58 2.74
0.5 of the way from Γ to V_2: -0.83 -0.82 -0.75 -0.67 -0.59 -0.52 -0.36 -0.20 0.06 0.15 0.21 0.33 2.04 2.10 2.20 2.61
The density of states per eV and atom, smeared by 0.1 eV, against the energy in eV from the Fermi level. An orbital's share counts only what lies in the atoms' spheres. Energies with no states are left out. Columns: total, N s, N p, Se p, Yb d, Yb f, Pb s, Pb p, up, down.
-8.0: 0.31 0.01 0.01 0.01 0.00 0.00 0.16 0.00 0.16 0.15
-7.8: 0.28 0.01 0.03 0.01 0.00 0.00 0.14 0.00 0.14 0.14
-7.6: 0.60 0.01 0.29 0.01 0.00 0.00 0.11 0.00 0.30 0.30
-7.4: 1.42 0.01 0.94 0.00 0.00 0.00 0.07 0.00 0.71 0.71
-7.2: 1.49 0.00 1.05 0.00 0.00 0.00 0.03 0.00 0.74 0.74
-7.0: 0.47 0.00 0.33 0.00 0.00 0.00 0.02 0.00 0.23 0.23
-6.8: 0.02 0.00 0.01 0.00 0.00 0.00 0.00 0.00 0.01 0.01
-6.6: 0.02 0.00 0.01 0.00 0.00 0.00 0.00 0.00 0.01 0.01
-6.4: 0.10 0.01 0.07 0.00 0.00 0.00 0.00 0.00 0.05 0.05
-6.2: 0.46 0.03 0.33 0.00 0.00 0.00 0.00 0.00 0.23 0.23
-6.0: 0.85 0.07 0.61 0.00 0.00 0.00 0.00 0.00 0.42 0.42
-5.8: 0.37 0.03 0.27 0.00 0.00 0.00 0.00 0.00 0.19 0.19
-5.6: 0.01 0.00 0.01 0.00 0.00 0.00 0.00 0.00 0.01 0.01
-5.0: 0.02 0.00 0.00 0.01 0.00 0.00 0.00 0.00 0.01 0.01
-4.8: 0.02 0.00 0.00 0.00 0.00 0.00 0.00 0.00 0.01 0.01
-4.6: 0.07 0.00 0.00 0.02 0.00 0.00 0.00 0.01 0.04 0.03
-4.4: 0.09 0.00 0.01 0.02 0.00 0.00 0.00 0.01 0.05 0.04
-4.2: 0.14 0.00 0.01 0.03 0.00 0.00 0.00 0.01 0.08 0.06
-4.0: 0.29 0.00 0.03 0.06 0.01 0.00 0.00 0.02 0.16 0.13
-3.8: 0.27 0.00 0.04 0.05 0.01 0.01 0.00 0.02 0.14 0.13
-3.6: 0.29 0.00 0.04 0.05 0.01 0.02 0.00 0.01 0.16 0.13
-3.4: 0.49 0.00 0.06 0.08 0.01 0.07 0.00 0.03 0.30 0.18
-3.2: 0.75 0.00 0.09 0.08 0.02 0.31 0.00 0.02 0.54 0.22
-3.0: 0.85 0.00 0.09 0.09 0.02 0.38 0.01 0.02 0.59 0.26
-2.8: 0.56 0.00 0.09 0.08 0.02 0.13 0.01 0.02 0.34 0.22
-2.6: 0.66 0.00 0.14 0.07 0.02 0.14 0.01 0.02 0.39 0.27
-2.4: 0.93 0.00 0.18 0.08 0.03 0.29 0.01 0.03 0.53 0.40
-2.2: 1.40 0.00 0.19 0.10 0.03 0.72 0.01 0.02 0.89 0.51
-2.0: 2.60 0.00 0.16 0.11 0.03 1.97 0.01 0.02 1.73 0.87
-1.8: 3.20 0.00 0.15 0.10 0.03 2.61 0.01 0.02 2.15 1.06
-1.6: 1.81 0.00 0.16 0.09 0.03 1.24 0.01 0.02 0.93 0.88
-1.4: 1.10 0.00 0.15 0.07 0.03 0.61 0.01 0.02 0.48 0.62
-1.2: 1.04 0.00 0.14 0.07 0.02 0.56 0.01 0.01 0.39 0.65
-1.0: 1.59 0.00 0.13 0.08 0.02 1.11 0.02 0.01 0.34 1.24
-0.8: 1.45 0.00 0.13 0.08 0.02 0.99 0.02 0.01 0.32 1.13
-0.6: 0.84 0.00 0.14 0.07 0.02 0.40 0.02 0.01 0.27 0.57
-0.4: 0.51 0.00 0.10 0.06 0.01 0.18 0.02 0.01 0.18 0.32
-0.2: 0.29 0.00 0.06 0.03 0.01 0.10 0.01 0.00 0.09 0.20
0.0: 0.32 0.00 0.02 0.01 0.00 0.24 0.01 0.00 0.02 0.30
0.2: 0.43 0.00 0.03 0.01 0.01 0.35 0.00 0.00 0.01 0.42
0.4: 0.17 0.00 0.02 0.00 0.00 0.12 0.00 0.00 0.00 0.16
0.6: 0.06 0.00 0.01 0.00 0.00 0.04 0.00 0.00 0.00 0.06
0.8: 0.03 0.00 0.01 0.00 0.00 0.01 0.00 0.00 0.00 0.03
1.0: 0.03 0.00 0.00 0.00 0.00 0.00 0.00 0.00 0.01 0.01
1.2: 0.04 0.00 0.00 0.00 0.00 0.00 0.00 0.01 0.02 0.02
1.4: 0.08 0.00 0.00 0.00 0.01 0.00 0.00 0.02 0.04 0.04
1.6: 0.10 0.00 0.01 0.00 0.01 0.00 0.00 0.03 0.05 0.05
1.8: 0.08 0.00 0.00 0.00 0.00 0.00 0.00 0.02 0.04 0.04
2.0: 0.06 0.00 0.00 0.00 0.00 0.00 0.00 0.02 0.03 0.03
2.2: 0.19 0.00 0.02 0.01 0.01 0.00 0.00 0.04 0.10 0.09
2.4: 0.48 0.00 0.13 0.01 0.02 0.00 0.00 0.06 0.24 0.23
2.6: 0.80 0.00 0.33 0.01 0.02 0.00 0.00 0.05 0.40 0.40
2.8: 1.05 0.00 0.47 0.02 0.03 0.00 0.00 0.05 0.52 0.53
3.0: 1.04 0.00 0.51 0.01 0.03 0.00 0.00 0.04 0.52 0.52
3.2: 0.91 0.00 0.43 0.01 0.04 0.00 0.00 0.04 0.46 0.45
3.4: 0.61 0.00 0.22 0.02 0.04 0.00 0.00 0.05 0.30 0.31
3.6: 0.47 0.00 0.13 0.02 0.04 0.00 0.00 0.06 0.24 0.23
3.8: 0.37 0.01 0.05 0.02 0.04 0.00 0.01 0.06 0.19 0.18
4.0: 0.40 0.01 0.05 0.02 0.05 0.00 0.01 0.06 0.21 0.19
4.2: 0.42 0.00 0.04 0.03 0.06 0.00 0.01 0.06 0.21 0.22
4.4: 0.37 0.00 0.03 0.03 0.05 0.00 0.01 0.06 0.18 0.20
4.6: 0.27 0.00 0.02 0.02 0.05 0.00 0.00 0.04 0.14 0.13
4.8: 0.36 0.00 0.02 0.03 0.06 0.00 0.00 0.04 0.18 0.17
5.0: 0.42 0.00 0.03 0.03 0.08 0.00 0.00 0.04 0.22 0.20
5.2: 0.52 0.00 0.03 0.04 0.10 0.00 0.01 0.06 0.26 0.26
5.4: 0.43 0.00 0.02 0.03 0.08 0.00 0.00 0.05 0.20 0.22
5.6: 0.44 0.00 0.02 0.02 0.09 0.00 0.00 0.04 0.22 0.21
5.8: 0.46 0.01 0.03 0.02 0.10 0.00 0.00 0.03 0.22 0.24
6.0: 0.42 0.01 0.02 0.02 0.09 0.00 0.00 0.04 0.22 0.21
6.2: 0.53 0.01 0.03 0.02 0.12 0.00 0.00 0.04 0.27 0.27
6.4: 0.50 0.01 0.03 0.01 0.12 0.00 0.00 0.03 0.25 0.25
6.6: 0.44 0.01 0.03 0.01 0.10 0.00 0.00 0.03 0.22 0.22
6.8: 0.49 0.01 0.03 0.01 0.12 0.00 0.00 0.03 0.26 0.24

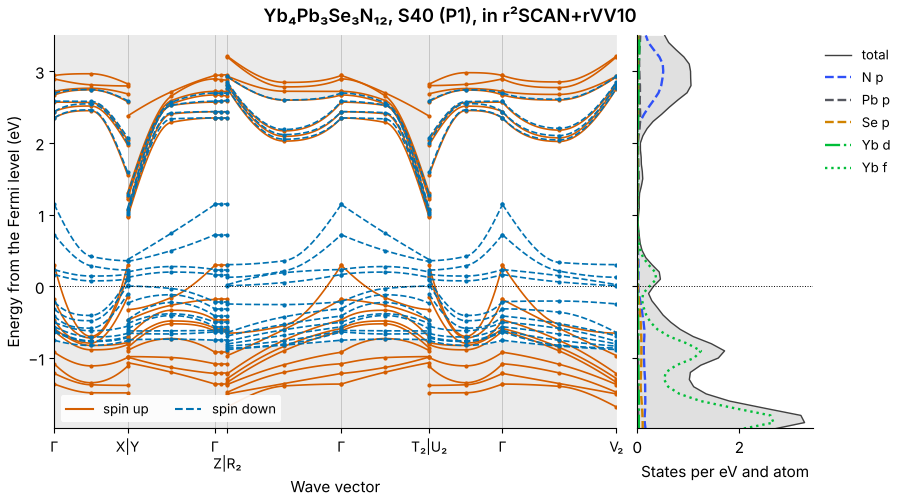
Bands and density of states of S40, in its cell of 22 atoms. It is a metal. Dots are calculated levels and lines join them in order of energy; only 16 bands round the Fermi level were kept for each spin, and any others lie in the grey areas.

S42, an ordered state, has 22 atoms in the cell that was calculated.
Its relaxation, from the learned potential's structure, with the volume in Å³/atom, the pressure in GPa, the largest force in eV/Å and the energy in meV/atom above the last step's:
22.595 +0.45 0.256 +1.88
23.049 +0.16 0.273 +1.99
22.595 +0.43 0.224 +1.71
22.145 +0.84 0.230 +2.15
22.514 +0.07 0.184 +0.18
22.663 -0.28 0.227 +0.49
22.758 -0.16 0.082 -0.04
22.750 -0.03 0.167 +0.03
22.640 +0.15 0.124 +0.11
22.647 +0.10 0.190 0.00
The relaxation didn't finish. Its last structure:
P1; a 3.903, b 4.699, c 27.263, α 94.8, β 90.1, γ 90.1
Yb 0.750 0.051 0.860
Yb 0.265 0.192 0.138
Yb 0.251 0.572 0.902
Yb 0.764 0.670 0.092
Pb 0.757 0.512 0.771
Pb 0.252 0.118 0.994
Pb 0.280 0.733 0.224
Se 0.774 0.255 0.223
Se 0.253 0.010 0.778
Se 0.753 0.616 0.986
N 0.626 0.072 0.363
N 0.133 0.126 0.637
N 0.764 0.171 0.097
N 0.251 0.078 0.906
N 0.573 0.768 0.548
N 0.074 0.423 0.453
N 0.198 0.595 0.435
N 0.705 0.595 0.566
N 0.266 0.694 0.135
N 0.751 0.553 0.858
N 0.259 0.316 0.655
N 0.762 0.893 0.343
Yb has 4 N at 2.24–2.37 Å; Pb has 1 N at 2.35–2.42 Å; N–N contacts of 1.10 Å.
By those neighbours, the Yb polyhedra share corners and edges with one another and form sheets; no two Pb share an anion; no two Se share an anion. All the bonds between cations and anions together form isolated groups and sheets.

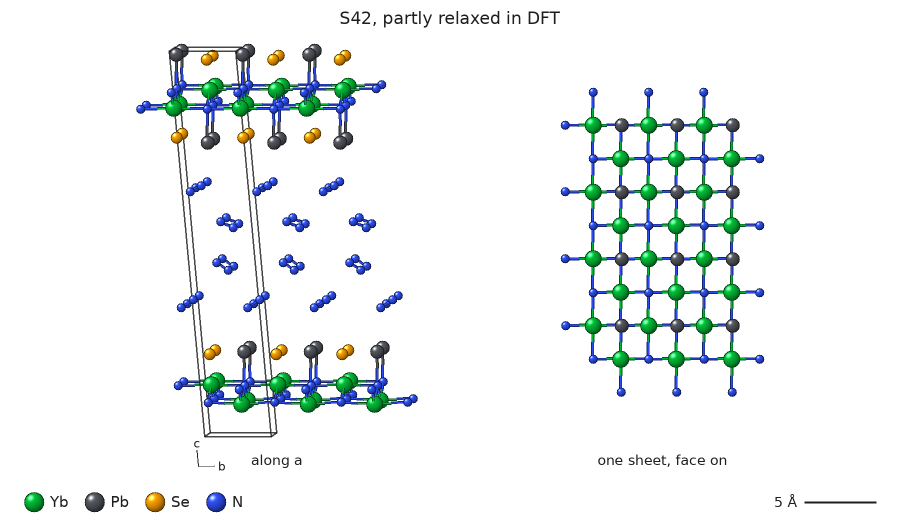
S42, partly relaxed in DFT, seen along a (left) and as one sheet, face on (right), with its conventional cell outlined.

Volume 22.65 Å³/atom. Energy +7.9 meV/atom above DFT's lowest, where the learned potential had +2.9 above its own lowest of these.
On the final k-mesh, 9×7×2, the largest force is 0.102 eV/Å.
It is a metal, with 0.335 states per eV and atom at the Fermi level (0.024 up and 0.311 down), whose weight in the atoms' spheres is 81% Yb f, 9% N p and 6% Se p.
The net moment's size is 3.83 μB for the 22 atoms, with N 0.00 to 0.23 and Yb 0.72 to 0.76 in the atoms' spheres.
Its band structure and density of states come from a separate run, which settled in another spin state with a net moment of 2.02 μB.
The relaxation and the bands in r²SCAN+rVV10 took 26305 s on 16 CPU cores (AMD EPYC), not counting earlier runs of it.
The bands nearest the Fermi level, in eV from it, for the up spin:
Γ: -0.96 -0.84 -0.79 -0.57 -0.50 -0.38 -0.31 -0.23 0.79 2.51 2.56 2.63 2.68 2.82 2.98 3.01
X: -0.96 -0.91 -0.88 -0.75 -0.69 -0.53 -0.38 -0.24 0.29 0.98 1.01 1.10 1.30 1.31 1.35 2.50
Y: -0.96 -0.84 -0.79 -0.57 -0.50 -0.38 -0.31 -0.23 0.79 2.50 2.57 2.63 2.69 2.80 2.98 3.01
Z: -0.90 -0.85 -0.77 -0.75 -0.64 -0.13 0.07 0.13 0.39 1.64 2.10 2.14 2.68 2.75 2.80 2.94
R_2: -1.33 -1.30 -1.07 -0.90 -0.89 -0.82 -0.72 -0.50 0.11 2.84 2.85 2.96 2.99 3.00 3.17 3.24
T_2: -0.90 -0.85 -0.77 -0.75 -0.64 -0.13 0.07 0.13 0.39 1.64 2.10 2.14 2.68 2.76 2.79 2.94
U_2: -1.33 -1.30 -1.07 -0.90 -0.89 -0.82 -0.72 -0.50 0.11 2.84 2.85 2.96 2.99 3.00 3.17 3.24
V_2: -0.96 -0.91 -0.88 -0.75 -0.69 -0.53 -0.38 -0.24 0.29 0.98 1.01 1.10 1.30 1.31 1.35 2.50
0.1 of the way from Γ to X: -0.96 -0.83 -0.79 -0.59 -0.45 -0.36 -0.31 -0.23 0.78 2.51 2.57 2.64 2.69 2.82 2.99 3.01
0.2 of the way from Γ to X: -0.96 -0.80 -0.78 -0.59 -0.38 -0.33 -0.29 -0.27 0.73 2.53 2.57 2.65 2.71 2.81 3.00 3.02
0.3 of the way from Γ to X: -0.96 -0.78 -0.73 -0.56 -0.35 -0.32 -0.30 -0.23 0.66 2.54 2.58 2.67 2.72 2.80 2.86 3.02
0.4 of the way from Γ to X: -0.94 -0.76 -0.68 -0.51 -0.41 -0.34 -0.28 -0.19 0.57 2.54 2.56 2.65 2.70 2.73 2.81 2.95
0.5 of the way from Γ to X: -0.93 -0.74 -0.67 -0.52 -0.43 -0.37 -0.29 -0.17 0.48 2.37 2.51 2.54 2.58 2.66 2.73 2.78
0.6 of the way from Γ to X: -0.91 -0.72 -0.70 -0.64 -0.42 -0.41 -0.30 -0.18 0.40 2.06 2.10 2.22 2.24 2.53 2.56 2.66
0.7 of the way from Γ to X: -0.88 -0.80 -0.72 -0.67 -0.55 -0.46 -0.33 -0.18 0.34 1.65 1.70 1.77 1.82 2.08 2.27 2.61
0.8 of the way from Γ to X: -0.92 -0.86 -0.72 -0.71 -0.64 -0.49 -0.41 -0.19 0.30 1.29 1.35 1.39 1.53 1.66 1.86 2.56
0.9 of the way from Γ to X: -0.94 -0.88 -0.82 -0.72 -0.67 -0.51 -0.41 -0.22 0.29 1.06 1.10 1.17 1.36 1.38 1.52 2.52
0.1 of the way from Y to Γ: -0.96 -0.84 -0.79 -0.57 -0.50 -0.38 -0.31 -0.23 0.79 2.50 2.57 2.63 2.69 2.80 2.98 3.01
0.2 of the way from Y to Γ: -0.96 -0.84 -0.79 -0.57 -0.50 -0.38 -0.31 -0.23 0.79 2.50 2.57 2.63 2.69 2.80 2.98 3.01
0.3 of the way from Y to Γ: -0.96 -0.84 -0.79 -0.57 -0.50 -0.38 -0.31 -0.23 0.79 2.50 2.57 2.63 2.69 2.80 2.98 3.01
0.4 of the way from Y to Γ: -0.96 -0.84 -0.79 -0.57 -0.50 -0.38 -0.31 -0.23 0.79 2.50 2.57 2.63 2.69 2.81 2.98 3.01
0.5 of the way from Y to Γ: -0.96 -0.84 -0.79 -0.57 -0.50 -0.38 -0.31 -0.23 0.79 2.50 2.56 2.63 2.68 2.81 2.98 3.01
0.6 of the way from Y to Γ: -0.96 -0.84 -0.79 -0.57 -0.50 -0.38 -0.31 -0.23 0.79 2.50 2.56 2.63 2.68 2.81 2.98 3.01
0.7 of the way from Y to Γ: -0.96 -0.84 -0.79 -0.57 -0.50 -0.38 -0.31 -0.23 0.79 2.51 2.56 2.63 2.68 2.81 2.98 3.01
0.8 of the way from Y to Γ: -0.96 -0.84 -0.79 -0.57 -0.50 -0.38 -0.31 -0.23 0.79 2.51 2.56 2.63 2.68 2.82 2.98 3.01
0.9 of the way from Y to Γ: -0.96 -0.84 -0.79 -0.57 -0.50 -0.38 -0.31 -0.23 0.79 2.51 2.56 2.63 2.68 2.82 2.98 3.01
0.1 of the way from Γ to Z: -0.96 -0.85 -0.79 -0.58 -0.51 -0.39 -0.32 -0.27 0.74 2.51 2.57 2.64 2.68 2.82 2.99 3.01
0.2 of the way from Γ to Z: -0.96 -0.87 -0.80 -0.61 -0.54 -0.43 -0.39 -0.36 0.61 2.52 2.59 2.65 2.69 2.83 3.00 3.03
0.3 of the way from Γ to Z: -0.96 -0.90 -0.83 -0.66 -0.59 -0.53 -0.48 -0.43 0.45 2.52 2.62 2.67 2.71 2.84 3.01 3.04
0.4 of the way from Γ to Z: -0.96 -0.93 -0.85 -0.72 -0.69 -0.61 -0.54 -0.51 0.31 2.53 2.62 2.70 2.75 2.85 3.02 3.06
0.5 of the way from Γ to Z: -1.00 -0.94 -0.86 -0.79 -0.73 -0.66 -0.59 -0.58 0.22 2.52 2.60 2.73 2.77 2.85 2.97 3.06
0.6 of the way from Γ to Z: -0.95 -0.93 -0.80 -0.77 -0.74 -0.64 -0.63 -0.59 0.15 2.46 2.53 2.69 2.79 2.82 2.90 3.05
0.7 of the way from Γ to Z: -0.92 -0.88 -0.78 -0.74 -0.66 -0.65 -0.43 -0.41 0.12 2.24 2.44 2.60 2.73 2.83 2.92 3.02
0.8 of the way from Γ to Z: -0.91 -0.86 -0.77 -0.74 -0.66 -0.45 -0.17 -0.05 0.10 1.97 2.32 2.42 2.70 2.80 2.88 2.96
0.9 of the way from Γ to Z: -0.91 -0.85 -0.77 -0.75 -0.64 -0.23 0.04 0.08 0.26 1.74 2.19 2.20 2.69 2.76 2.82 2.94
0.1 of the way from R_2 to Γ: -1.32 -1.23 -1.07 -0.90 -0.87 -0.81 -0.71 -0.50 0.11 2.82 2.83 2.94 2.99 3.04 3.15 3.21
0.2 of the way from R_2 to Γ: -1.20 -1.13 -1.09 -0.90 -0.85 -0.77 -0.69 -0.51 0.12 2.76 2.81 2.91 3.00 3.07 3.13 3.15
0.3 of the way from R_2 to Γ: -1.12 -1.08 -1.00 -0.90 -0.85 -0.72 -0.63 -0.51 0.13 2.66 2.75 2.85 2.96 3.03 3.08 3.15
0.4 of the way from R_2 to Γ: -1.12 -0.98 -0.90 -0.87 -0.84 -0.67 -0.55 -0.50 0.15 2.41 2.48 2.57 2.79 2.90 2.93 2.98
0.5 of the way from R_2 to Γ: -0.96 -0.90 -0.85 -0.80 -0.74 -0.60 -0.50 -0.45 0.19 2.06 2.13 2.21 2.71 2.77 2.86 2.87
0.6 of the way from R_2 to Γ: -0.94 -0.88 -0.83 -0.75 -0.71 -0.53 -0.42 -0.41 0.26 2.22 2.32 2.43 2.66 2.72 2.78 2.84
0.7 of the way from R_2 to Γ: -0.97 -0.85 -0.78 -0.72 -0.62 -0.47 -0.40 -0.37 0.39 2.58 2.65 2.71 2.72 2.81 2.98 3.04
0.8 of the way from R_2 to Γ: -0.97 -0.85 -0.78 -0.64 -0.45 -0.42 -0.38 -0.34 0.56 2.55 2.61 2.67 2.71 2.84 3.03 3.04
0.9 of the way from R_2 to Γ: -0.96 -0.84 -0.79 -0.60 -0.46 -0.37 -0.32 -0.28 0.72 2.52 2.58 2.64 2.69 2.83 3.00 3.02
0.1 of the way from Γ to T_2: -0.96 -0.85 -0.79 -0.58 -0.51 -0.39 -0.32 -0.27 0.74 2.51 2.57 2.64 2.68 2.82 2.99 3.01
0.2 of the way from Γ to T_2: -0.96 -0.87 -0.80 -0.61 -0.54 -0.43 -0.39 -0.36 0.61 2.52 2.59 2.65 2.68 2.84 3.00 3.03
0.3 of the way from Γ to T_2: -0.96 -0.90 -0.83 -0.66 -0.59 -0.53 -0.48 -0.43 0.45 2.53 2.61 2.66 2.71 2.85 3.01 3.04
0.4 of the way from Γ to T_2: -0.96 -0.93 -0.85 -0.72 -0.69 -0.61 -0.54 -0.51 0.31 2.54 2.61 2.70 2.75 2.86 3.02 3.06
0.5 of the way from Γ to T_2: -1.00 -0.94 -0.86 -0.79 -0.73 -0.66 -0.59 -0.58 0.22 2.52 2.59 2.73 2.77 2.84 3.01 3.06
0.6 of the way from Γ to T_2: -0.95 -0.93 -0.80 -0.77 -0.74 -0.64 -0.63 -0.59 0.15 2.45 2.55 2.65 2.78 2.85 2.93 3.03
0.7 of the way from Γ to T_2: -0.92 -0.88 -0.78 -0.74 -0.66 -0.65 -0.43 -0.41 0.12 2.24 2.45 2.58 2.73 2.83 2.92 3.02
0.8 of the way from Γ to T_2: -0.91 -0.86 -0.77 -0.74 -0.66 -0.45 -0.17 -0.05 0.10 1.97 2.32 2.41 2.71 2.80 2.88 2.96
0.9 of the way from Γ to T_2: -0.91 -0.85 -0.77 -0.75 -0.64 -0.23 0.04 0.08 0.26 1.74 2.19 2.20 2.70 2.74 2.83 2.94
0.1 of the way from U_2 to Γ: -1.32 -1.23 -1.07 -0.90 -0.87 -0.81 -0.71 -0.50 0.11 2.82 2.84 2.94 3.00 3.04 3.15 3.21
0.2 of the way from U_2 to Γ: -1.20 -1.13 -1.09 -0.90 -0.85 -0.77 -0.69 -0.51 0.12 2.76 2.81 2.91 3.01 3.06 3.14 3.15
0.3 of the way from U_2 to Γ: -1.12 -1.08 -1.00 -0.90 -0.85 -0.72 -0.63 -0.51 0.13 2.66 2.76 2.85 2.96 3.02 3.08 3.17
0.4 of the way from U_2 to Γ: -1.12 -0.98 -0.90 -0.87 -0.84 -0.67 -0.55 -0.50 0.15 2.41 2.48 2.57 2.78 2.92 2.92 2.98
0.5 of the way from U_2 to Γ: -0.96 -0.90 -0.85 -0.80 -0.74 -0.60 -0.50 -0.45 0.19 2.06 2.13 2.21 2.71 2.77 2.86 2.87
0.6 of the way from U_2 to Γ: -0.94 -0.88 -0.83 -0.75 -0.71 -0.53 -0.42 -0.41 0.26 2.22 2.32 2.43 2.66 2.72 2.78 2.83
0.7 of the way from U_2 to Γ: -0.97 -0.85 -0.78 -0.72 -0.62 -0.47 -0.40 -0.37 0.39 2.58 2.65 2.70 2.73 2.80 2.98 3.04
0.8 of the way from U_2 to Γ: -0.97 -0.85 -0.78 -0.64 -0.45 -0.42 -0.38 -0.34 0.56 2.54 2.61 2.67 2.71 2.83 3.02 3.04
0.9 of the way from U_2 to Γ: -0.96 -0.84 -0.79 -0.60 -0.46 -0.37 -0.32 -0.28 0.72 2.52 2.58 2.64 2.69 2.82 3.00 3.02
0.1 of the way from Γ to V_2: -0.96 -0.83 -0.79 -0.59 -0.45 -0.36 -0.31 -0.23 0.78 2.51 2.57 2.64 2.69 2.82 2.99 3.01
0.2 of the way from Γ to V_2: -0.96 -0.80 -0.78 -0.59 -0.38 -0.33 -0.29 -0.27 0.73 2.53 2.57 2.65 2.71 2.81 3.00 3.01
0.3 of the way from Γ to V_2: -0.96 -0.78 -0.73 -0.56 -0.35 -0.32 -0.30 -0.23 0.66 2.54 2.58 2.67 2.72 2.80 2.86 3.01
0.4 of the way from Γ to V_2: -0.94 -0.76 -0.68 -0.51 -0.41 -0.34 -0.28 -0.19 0.57 2.54 2.57 2.64 2.71 2.73 2.81 2.95
0.5 of the way from Γ to V_2: -0.93 -0.74 -0.67 -0.52 -0.43 -0.37 -0.29 -0.17 0.48 2.37 2.51 2.54 2.58 2.66 2.73 2.78
0.6 of the way from Γ to V_2: -0.91 -0.72 -0.70 -0.64 -0.42 -0.41 -0.30 -0.18 0.40 2.06 2.10 2.22 2.24 2.53 2.56 2.66
0.7 of the way from Γ to V_2: -0.88 -0.80 -0.72 -0.67 -0.55 -0.46 -0.33 -0.18 0.34 1.65 1.70 1.77 1.82 2.08 2.27 2.60
0.8 of the way from Γ to V_2: -0.92 -0.86 -0.72 -0.71 -0.64 -0.49 -0.41 -0.19 0.30 1.29 1.35 1.39 1.53 1.66 1.86 2.56
0.9 of the way from Γ to V_2: -0.94 -0.88 -0.82 -0.72 -0.67 -0.51 -0.41 -0.22 0.29 1.06 1.10 1.17 1.36 1.38 1.52 2.52
The bands nearest the Fermi level, in eV from it, for the down spin:
Γ: -0.74 -0.71 -0.62 -0.55 -0.43 -0.41 -0.34 -0.07 0.23 0.68 0.83 2.51 2.56 2.63 2.69 2.84
X: -0.71 -0.71 -0.65 -0.61 -0.56 -0.46 -0.26 0.01 0.12 0.16 0.38 0.96 1.05 1.13 1.34 1.39
Y: -0.74 -0.71 -0.62 -0.55 -0.43 -0.41 -0.34 -0.07 0.23 0.68 0.83 2.50 2.57 2.63 2.70 2.83
Z: -0.84 -0.71 -0.70 -0.60 -0.47 -0.10 0.06 0.11 0.19 0.25 0.43 1.65 2.12 2.16 2.68 2.75
R_2: -0.95 -0.88 -0.86 -0.85 -0.79 -0.77 -0.64 -0.26 0.01 0.04 0.34 2.83 2.85 2.96 2.99 3.00
T_2: -0.84 -0.71 -0.70 -0.60 -0.47 -0.10 0.06 0.11 0.19 0.25 0.43 1.65 2.12 2.16 2.68 2.76
U_2: -0.95 -0.88 -0.86 -0.85 -0.79 -0.77 -0.64 -0.26 0.01 0.04 0.34 2.83 2.85 2.96 2.99 3.00
V_2: -0.71 -0.71 -0.65 -0.61 -0.56 -0.46 -0.26 0.01 0.12 0.16 0.38 0.96 1.05 1.13 1.34 1.39
0.1 of the way from Γ to X: -0.75 -0.71 -0.60 -0.53 -0.46 -0.42 -0.29 -0.07 0.23 0.67 0.82 2.51 2.57 2.64 2.70 2.84
0.2 of the way from Γ to X: -0.76 -0.70 -0.57 -0.53 -0.46 -0.40 -0.22 -0.05 0.22 0.65 0.77 2.53 2.58 2.65 2.72 2.84
0.3 of the way from Γ to X: -0.77 -0.69 -0.59 -0.52 -0.40 -0.34 -0.17 -0.02 0.22 0.61 0.70 2.54 2.58 2.67 2.74 2.82
0.4 of the way from Γ to X: -0.77 -0.67 -0.62 -0.49 -0.38 -0.24 -0.12 0.01 0.21 0.55 0.61 2.55 2.57 2.67 2.71 2.75
0.5 of the way from Γ to X: -0.76 -0.67 -0.63 -0.47 -0.39 -0.21 -0.06 0.03 0.20 0.47 0.53 2.40 2.51 2.56 2.58 2.69
0.6 of the way from Γ to X: -0.76 -0.67 -0.62 -0.47 -0.43 -0.27 -0.09 0.08 0.19 0.38 0.46 2.08 2.12 2.23 2.25 2.54
0.7 of the way from Γ to X: -0.75 -0.67 -0.60 -0.49 -0.47 -0.38 -0.17 0.09 0.18 0.30 0.45 1.67 1.72 1.79 1.84 2.09
0.8 of the way from Γ to X: -0.74 -0.65 -0.58 -0.53 -0.50 -0.46 -0.27 0.06 0.16 0.22 0.43 1.31 1.36 1.43 1.60 1.68
0.9 of the way from Γ to X: -0.76 -0.66 -0.60 -0.58 -0.55 -0.47 -0.28 0.02 0.14 0.17 0.39 1.06 1.12 1.21 1.40 1.49
0.1 of the way from Y to Γ: -0.74 -0.71 -0.62 -0.55 -0.43 -0.41 -0.34 -0.07 0.23 0.68 0.83 2.50 2.57 2.63 2.70 2.83
0.2 of the way from Y to Γ: -0.74 -0.71 -0.62 -0.55 -0.43 -0.41 -0.34 -0.07 0.23 0.68 0.83 2.50 2.57 2.63 2.69 2.83
0.3 of the way from Y to Γ: -0.74 -0.71 -0.62 -0.55 -0.43 -0.41 -0.34 -0.07 0.23 0.68 0.83 2.50 2.57 2.63 2.69 2.83
0.4 of the way from Y to Γ: -0.74 -0.71 -0.62 -0.55 -0.43 -0.41 -0.34 -0.07 0.23 0.68 0.83 2.50 2.57 2.63 2.69 2.83
0.5 of the way from Y to Γ: -0.74 -0.71 -0.62 -0.55 -0.43 -0.41 -0.34 -0.07 0.23 0.68 0.83 2.51 2.57 2.63 2.69 2.84
0.6 of the way from Y to Γ: -0.74 -0.71 -0.62 -0.55 -0.43 -0.41 -0.34 -0.07 0.23 0.68 0.83 2.51 2.57 2.63 2.69 2.84
0.7 of the way from Y to Γ: -0.74 -0.71 -0.62 -0.55 -0.43 -0.41 -0.34 -0.07 0.23 0.68 0.83 2.51 2.56 2.63 2.69 2.84
0.8 of the way from Y to Γ: -0.74 -0.71 -0.62 -0.55 -0.43 -0.41 -0.34 -0.07 0.23 0.68 0.83 2.51 2.56 2.63 2.69 2.84
0.9 of the way from Y to Γ: -0.74 -0.71 -0.62 -0.55 -0.43 -0.41 -0.34 -0.07 0.23 0.68 0.83 2.51 2.56 2.63 2.69 2.84
0.1 of the way from Γ to Z: -0.76 -0.73 -0.62 -0.57 -0.45 -0.42 -0.35 -0.09 0.22 0.65 0.78 2.51 2.57 2.64 2.69 2.85
0.2 of the way from Γ to Z: -0.79 -0.78 -0.64 -0.60 -0.48 -0.44 -0.37 -0.13 0.20 0.57 0.66 2.52 2.60 2.65 2.69 2.86
0.3 of the way from Γ to Z: -0.83 -0.82 -0.68 -0.64 -0.54 -0.47 -0.40 -0.20 0.17 0.48 0.52 2.53 2.63 2.67 2.71 2.87
0.4 of the way from Γ to Z: -0.87 -0.85 -0.73 -0.68 -0.59 -0.50 -0.44 -0.29 0.15 0.38 0.40 2.54 2.64 2.70 2.75 2.87
0.5 of the way from Γ to Z: -0.90 -0.86 -0.77 -0.72 -0.63 -0.52 -0.47 -0.36 0.13 0.30 0.32 2.53 2.61 2.73 2.78 2.87
0.6 of the way from Γ to Z: -0.88 -0.87 -0.78 -0.73 -0.65 -0.53 -0.47 -0.40 0.11 0.24 0.27 2.48 2.54 2.70 2.80 2.84
0.7 of the way from Γ to Z: -0.85 -0.83 -0.71 -0.65 -0.55 -0.50 -0.37 -0.35 0.10 0.20 0.25 2.26 2.46 2.62 2.73 2.83
0.8 of the way from Γ to Z: -0.84 -0.76 -0.70 -0.62 -0.48 -0.38 -0.16 -0.05 0.10 0.19 0.25 1.98 2.35 2.44 2.71 2.81
0.9 of the way from Γ to Z: -0.84 -0.72 -0.70 -0.61 -0.48 -0.19 0.01 0.10 0.16 0.21 0.33 1.75 2.22 2.22 2.69 2.76
0.1 of the way from R_2 to Γ: -0.95 -0.88 -0.86 -0.85 -0.78 -0.76 -0.62 -0.26 0.02 0.04 0.33 2.81 2.84 2.94 2.99 3.04
0.2 of the way from R_2 to Γ: -0.94 -0.88 -0.86 -0.83 -0.77 -0.75 -0.57 -0.26 0.03 0.05 0.32 2.76 2.81 2.91 3.01 3.07
0.3 of the way from R_2 to Γ: -0.92 -0.87 -0.86 -0.81 -0.74 -0.70 -0.49 -0.26 0.04 0.08 0.31 2.67 2.76 2.85 2.97 3.03
0.4 of the way from R_2 to Γ: -0.90 -0.86 -0.83 -0.79 -0.69 -0.64 -0.42 -0.25 0.06 0.12 0.31 2.43 2.50 2.58 2.79 2.90
0.5 of the way from R_2 to Γ: -0.84 -0.79 -0.77 -0.73 -0.64 -0.56 -0.36 -0.22 0.07 0.19 0.32 2.08 2.15 2.23 2.71 2.77
0.6 of the way from R_2 to Γ: -0.78 -0.74 -0.73 -0.68 -0.65 -0.49 -0.30 -0.18 0.12 0.28 0.37 2.23 2.33 2.44 2.67 2.73
0.7 of the way from R_2 to Γ: -0.82 -0.76 -0.65 -0.64 -0.54 -0.47 -0.27 -0.14 0.16 0.41 0.46 2.58 2.66 2.71 2.73 2.82
0.8 of the way from R_2 to Γ: -0.80 -0.74 -0.61 -0.56 -0.52 -0.46 -0.28 -0.10 0.20 0.55 0.62 2.55 2.61 2.67 2.72 2.86
0.9 of the way from R_2 to Γ: -0.76 -0.72 -0.61 -0.55 -0.47 -0.44 -0.31 -0.08 0.22 0.64 0.77 2.52 2.58 2.64 2.70 2.85
0.1 of the way from Γ to T_2: -0.76 -0.73 -0.62 -0.57 -0.45 -0.42 -0.35 -0.09 0.22 0.65 0.78 2.51 2.57 2.64 2.69 2.85
0.2 of the way from Γ to T_2: -0.79 -0.78 -0.64 -0.60 -0.48 -0.44 -0.37 -0.13 0.20 0.57 0.66 2.52 2.60 2.65 2.69 2.86
0.3 of the way from Γ to T_2: -0.83 -0.82 -0.68 -0.64 -0.54 -0.47 -0.40 -0.20 0.17 0.48 0.52 2.53 2.62 2.67 2.71 2.87
0.4 of the way from Γ to T_2: -0.87 -0.85 -0.73 -0.68 -0.59 -0.50 -0.44 -0.29 0.15 0.38 0.40 2.54 2.63 2.70 2.75 2.87
0.5 of the way from Γ to T_2: -0.90 -0.86 -0.77 -0.72 -0.63 -0.52 -0.47 -0.36 0.13 0.30 0.32 2.54 2.61 2.73 2.77 2.85
0.6 of the way from Γ to T_2: -0.88 -0.87 -0.78 -0.73 -0.65 -0.53 -0.47 -0.40 0.11 0.24 0.27 2.47 2.56 2.66 2.79 2.86
0.7 of the way from Γ to T_2: -0.85 -0.83 -0.71 -0.65 -0.55 -0.50 -0.37 -0.35 0.10 0.20 0.25 2.26 2.47 2.60 2.74 2.84
0.8 of the way from Γ to T_2: -0.84 -0.76 -0.70 -0.62 -0.48 -0.38 -0.16 -0.05 0.10 0.19 0.25 1.98 2.35 2.44 2.71 2.80
0.9 of the way from Γ to T_2: -0.84 -0.72 -0.70 -0.61 -0.48 -0.19 0.01 0.10 0.16 0.21 0.33 1.75 2.22 2.22 2.70 2.75
0.1 of the way from U_2 to Γ: -0.95 -0.88 -0.86 -0.85 -0.78 -0.76 -0.62 -0.26 0.02 0.04 0.33 2.81 2.84 2.94 2.99 3.04
0.2 of the way from U_2 to Γ: -0.94 -0.88 -0.86 -0.83 -0.77 -0.75 -0.57 -0.26 0.03 0.05 0.32 2.76 2.81 2.91 3.01 3.07
0.3 of the way from U_2 to Γ: -0.92 -0.87 -0.86 -0.81 -0.74 -0.70 -0.49 -0.26 0.04 0.08 0.31 2.67 2.76 2.85 2.96 3.02
0.4 of the way from U_2 to Γ: -0.90 -0.86 -0.83 -0.79 -0.69 -0.64 -0.42 -0.25 0.06 0.12 0.31 2.43 2.50 2.58 2.79 2.92
0.5 of the way from U_2 to Γ: -0.84 -0.79 -0.77 -0.73 -0.64 -0.56 -0.36 -0.22 0.07 0.19 0.32 2.08 2.15 2.23 2.71 2.78
0.6 of the way from U_2 to Γ: -0.78 -0.74 -0.73 -0.68 -0.65 -0.49 -0.30 -0.18 0.12 0.28 0.37 2.23 2.33 2.44 2.67 2.73
0.7 of the way from U_2 to Γ: -0.82 -0.76 -0.65 -0.64 -0.54 -0.47 -0.27 -0.14 0.16 0.41 0.46 2.58 2.66 2.70 2.74 2.81
0.8 of the way from U_2 to Γ: -0.80 -0.74 -0.61 -0.56 -0.52 -0.46 -0.28 -0.10 0.20 0.55 0.62 2.55 2.61 2.67 2.72 2.86
0.9 of the way from U_2 to Γ: -0.76 -0.72 -0.61 -0.55 -0.47 -0.44 -0.31 -0.08 0.22 0.64 0.77 2.52 2.58 2.64 2.70 2.85
0.1 of the way from Γ to V_2: -0.75 -0.71 -0.60 -0.53 -0.46 -0.42 -0.29 -0.07 0.23 0.67 0.82 2.51 2.57 2.64 2.70 2.84
0.2 of the way from Γ to V_2: -0.76 -0.70 -0.57 -0.53 -0.46 -0.40 -0.22 -0.05 0.22 0.65 0.77 2.53 2.58 2.65 2.72 2.84
0.3 of the way from Γ to V_2: -0.77 -0.69 -0.59 -0.52 -0.40 -0.34 -0.17 -0.02 0.22 0.61 0.70 2.54 2.58 2.68 2.74 2.82
0.4 of the way from Γ to V_2: -0.77 -0.67 -0.62 -0.49 -0.38 -0.24 -0.12 0.01 0.21 0.55 0.61 2.54 2.58 2.66 2.71 2.75
0.5 of the way from Γ to V_2: -0.76 -0.67 -0.63 -0.47 -0.39 -0.21 -0.06 0.03 0.20 0.47 0.53 2.40 2.51 2.56 2.58 2.69
0.6 of the way from Γ to V_2: -0.76 -0.67 -0.62 -0.47 -0.43 -0.27 -0.09 0.08 0.19 0.38 0.46 2.08 2.12 2.24 2.24 2.54
0.7 of the way from Γ to V_2: -0.75 -0.67 -0.60 -0.49 -0.47 -0.38 -0.17 0.09 0.18 0.30 0.45 1.67 1.72 1.79 1.84 2.09
0.8 of the way from Γ to V_2: -0.74 -0.65 -0.58 -0.53 -0.50 -0.46 -0.27 0.06 0.16 0.22 0.43 1.31 1.36 1.43 1.60 1.68
0.9 of the way from Γ to V_2: -0.76 -0.66 -0.60 -0.58 -0.55 -0.47 -0.28 0.02 0.14 0.17 0.39 1.06 1.12 1.21 1.40 1.49
The density of states per eV and atom, smeared by 0.1 eV, against the energy in eV from the Fermi level. An orbital's share counts only what lies in the atoms' spheres. Energies with no states are left out. Columns: total, N s, N p, Se p, Yb d, Yb f, Pb s, Pb p, up, down.
-8.0: 0.25 0.01 0.01 0.01 0.00 0.00 0.13 0.00 0.13 0.13
-7.8: 0.31 0.01 0.02 0.01 0.00 0.00 0.16 0.00 0.15 0.16
-7.6: 0.47 0.01 0.17 0.01 0.00 0.00 0.13 0.00 0.23 0.23
-7.4: 1.14 0.01 0.71 0.00 0.00 0.00 0.08 0.00 0.57 0.57
-7.2: 1.45 0.01 1.01 0.00 0.00 0.00 0.04 0.00 0.72 0.72
-7.0: 0.97 0.00 0.70 0.00 0.00 0.00 0.02 0.00 0.48 0.48
-6.8: 0.08 0.00 0.05 0.00 0.00 0.00 0.01 0.00 0.04 0.04
-6.4: 0.06 0.00 0.04 0.00 0.00 0.00 0.00 0.00 0.03 0.03
-6.2: 0.27 0.02 0.19 0.00 0.00 0.00 0.00 0.00 0.13 0.13
-6.0: 0.73 0.06 0.53 0.00 0.00 0.00 0.00 0.00 0.37 0.37
-5.8: 0.70 0.06 0.51 0.00 0.00 0.00 0.00 0.00 0.35 0.35
-5.6: 0.04 0.00 0.03 0.00 0.00 0.00 0.00 0.00 0.02 0.02
-5.0: 0.02 0.00 0.00 0.00 0.00 0.00 0.00 0.00 0.01 0.01
-4.8: 0.02 0.00 0.00 0.00 0.00 0.00 0.00 0.00 0.01 0.01
-4.6: 0.05 0.00 0.00 0.01 0.00 0.00 0.00 0.00 0.03 0.03
-4.4: 0.09 0.00 0.01 0.02 0.00 0.00 0.00 0.01 0.05 0.05
-4.2: 0.11 0.00 0.01 0.02 0.00 0.00 0.00 0.01 0.06 0.05
-4.0: 0.28 0.00 0.03 0.06 0.01 0.00 0.00 0.02 0.15 0.13
-3.8: 0.29 0.00 0.04 0.06 0.01 0.01 0.00 0.02 0.14 0.15
-3.6: 0.27 0.00 0.04 0.05 0.01 0.02 0.00 0.01 0.14 0.13
-3.4: 0.45 0.00 0.06 0.07 0.01 0.07 0.00 0.02 0.25 0.20
-3.2: 0.78 0.00 0.09 0.08 0.02 0.32 0.00 0.03 0.47 0.32
-3.0: 0.81 0.00 0.09 0.08 0.02 0.36 0.01 0.02 0.51 0.31
-2.8: 0.58 0.00 0.09 0.08 0.02 0.14 0.01 0.02 0.32 0.26
-2.6: 0.64 0.00 0.13 0.07 0.02 0.14 0.01 0.02 0.36 0.29
-2.4: 0.90 0.00 0.18 0.07 0.03 0.28 0.01 0.03 0.48 0.42
-2.2: 1.39 0.00 0.19 0.10 0.03 0.72 0.01 0.02 0.81 0.58
-2.0: 2.61 0.00 0.17 0.11 0.03 1.97 0.01 0.02 1.65 0.96
-1.8: 3.15 0.00 0.14 0.10 0.03 2.56 0.01 0.02 1.84 1.30
-1.6: 1.85 0.00 0.16 0.09 0.03 1.26 0.01 0.02 0.79 1.06
-1.4: 1.14 0.00 0.16 0.07 0.03 0.63 0.01 0.02 0.44 0.70
-1.2: 1.06 0.00 0.14 0.08 0.02 0.57 0.01 0.01 0.48 0.58
-1.0: 1.56 0.00 0.13 0.08 0.02 1.09 0.02 0.01 0.54 1.02
-0.8: 1.44 0.00 0.13 0.08 0.02 0.97 0.02 0.01 0.57 0.86
-0.6: 0.88 0.00 0.14 0.08 0.02 0.41 0.02 0.01 0.39 0.49
-0.4: 0.56 0.00 0.11 0.07 0.02 0.19 0.02 0.01 0.27 0.28
-0.2: 0.31 0.00 0.06 0.04 0.01 0.10 0.01 0.00 0.11 0.20
0.0: 0.32 0.00 0.03 0.02 0.00 0.23 0.01 0.00 0.05 0.27
0.2: 0.40 0.00 0.02 0.01 0.00 0.33 0.00 0.00 0.11 0.29
0.4: 0.21 0.00 0.02 0.00 0.00 0.15 0.00 0.00 0.06 0.16
0.6: 0.07 0.00 0.01 0.00 0.00 0.04 0.00 0.00 0.02 0.05
0.8: 0.02 0.00 0.01 0.00 0.00 0.01 0.00 0.00 0.01 0.01
1.0: 0.02 0.00 0.00 0.00 0.00 0.00 0.00 0.00 0.01 0.01
1.2: 0.03 0.00 0.00 0.00 0.00 0.00 0.00 0.01 0.02 0.01
1.4: 0.07 0.00 0.00 0.00 0.00 0.00 0.00 0.02 0.04 0.03
1.6: 0.10 0.00 0.01 0.00 0.01 0.00 0.00 0.03 0.05 0.05
1.8: 0.08 0.00 0.00 0.00 0.00 0.00 0.00 0.02 0.04 0.04
2.0: 0.06 0.00 0.00 0.00 0.00 0.00 0.00 0.01 0.03 0.03
2.2: 0.13 0.00 0.01 0.01 0.01 0.00 0.00 0.03 0.07 0.06
2.4: 0.32 0.00 0.05 0.01 0.02 0.00 0.00 0.06 0.16 0.16
2.6: 0.67 0.00 0.25 0.01 0.02 0.00 0.00 0.04 0.33 0.33
2.8: 1.07 0.00 0.46 0.02 0.03 0.00 0.00 0.06 0.54 0.53
3.0: 1.03 0.00 0.49 0.01 0.03 0.00 0.00 0.04 0.51 0.51
3.2: 1.07 0.00 0.52 0.01 0.04 0.00 0.00 0.04 0.54 0.53
3.4: 0.72 0.00 0.32 0.02 0.04 0.00 0.00 0.04 0.36 0.36
3.6: 0.46 0.00 0.13 0.02 0.04 0.00 0.00 0.05 0.23 0.23
3.8: 0.35 0.00 0.04 0.01 0.04 0.00 0.00 0.06 0.18 0.18
4.0: 0.39 0.01 0.05 0.02 0.05 0.00 0.01 0.06 0.20 0.19
4.2: 0.45 0.01 0.05 0.03 0.06 0.00 0.01 0.07 0.23 0.23
4.4: 0.41 0.00 0.04 0.03 0.06 0.00 0.01 0.06 0.21 0.21
4.6: 0.29 0.00 0.02 0.02 0.04 0.00 0.00 0.04 0.14 0.15
4.8: 0.35 0.00 0.02 0.03 0.06 0.00 0.00 0.04 0.18 0.17
5.0: 0.39 0.00 0.03 0.03 0.07 0.00 0.00 0.04 0.20 0.19
5.2: 0.48 0.00 0.03 0.04 0.09 0.00 0.01 0.05 0.24 0.24
5.4: 0.47 0.00 0.03 0.03 0.10 0.00 0.00 0.05 0.23 0.24
5.6: 0.40 0.00 0.02 0.03 0.08 0.00 0.00 0.04 0.20 0.20
5.8: 0.43 0.00 0.02 0.02 0.10 0.00 0.00 0.03 0.22 0.21
6.0: 0.44 0.01 0.03 0.02 0.10 0.00 0.00 0.04 0.22 0.22
6.2: 0.54 0.01 0.03 0.02 0.12 0.00 0.00 0.04 0.27 0.27
6.4: 0.49 0.01 0.03 0.01 0.12 0.00 0.00 0.03 0.24 0.25
6.6: 0.42 0.01 0.03 0.01 0.10 0.00 0.00 0.03 0.21 0.21
6.8: 0.49 0.01 0.03 0.01 0.12 0.00 0.00 0.03 0.25 0.24
7.0: 0.60 0.01 0.03 0.01 0.16 0.00 0.00 0.03 0.30 0.30
7.2: 0.56 0.01 0.03 0.01 0.15 0.00 0.00 0.02 0.28 0.28
7.4: 0.54 0.01 0.03 0.01 0.15 0.00 0.00 0.02 0.27 0.27
7.6: 0.58 0.01 0.04 0.01 0.15 0.00 0.00 0.02 0.29 0.29
7.8: 0.62 0.01 0.04 0.01 0.15 0.00 0.00 0.02 0.32 0.30
8.0: 0.80 0.01 0.05 0.02 0.20 0.00 0.00 0.03 0.41 0.38
8.2: 0.77 0.01 0.06 0.01 0.22 0.00 0.00 0.02 0.38 0.39
8.4: 0.68 0.01 0.05 0.01 0.18 0.00 0.00 0.02 0.33 0.35
8.6: 0.53 0.01 0.04 0.01 0.11 0.00 0.00 0.02 0.26 0.27
8.8: 0.46 0.01 0.03 0.01 0.08 0.00 0.00 0.01 0.23 0.23
9.0: 0.43 0.01 0.03 0.01 0.07 0.00 0.00 0.01 0.21 0.22
9.2: 0.40 0.01 0.03 0.01 0.06 0.00 0.00 0.01 0.19 0.20
9.4: 0.35 0.01 0.02 0.01 0.06 0.00 0.00 0.01 0.18 0.17

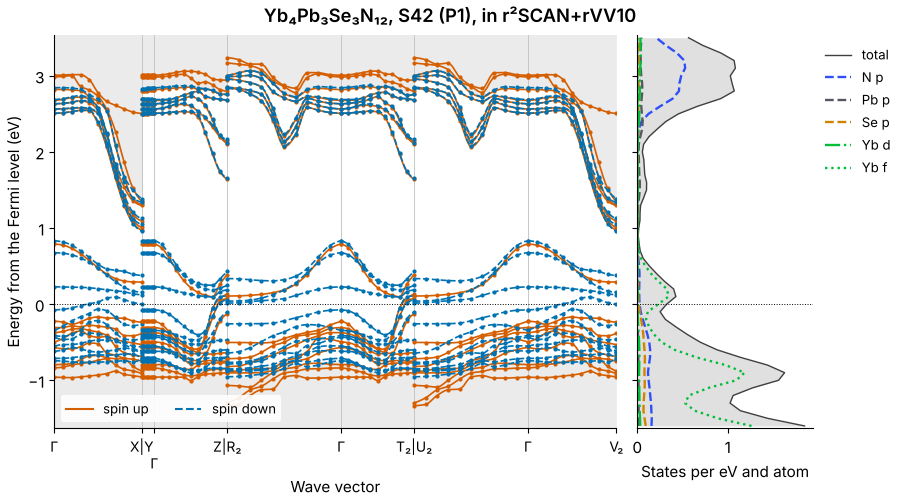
Bands and density of states of S42, in its cell of 22 atoms. It is a metal. Dots are calculated levels and lines join them in order of energy; only 16 bands round the Fermi level were kept for each spin, and any others lie in the grey areas.
